# The electronic structure of CsRbZn3AuH9, state by state

The nominal charges in CsRbZn3AuH9 are Cs +1, Rb +1, Zn +2, Au +1 and H -1. A search with a learned interatomic potential found its low states, of which a few were chosen to stand for the rest. The states were relaxed in DFT (VASP 6.6.1, r²SCAN+rVV10, PAW, a cutoff of 600 eV, no spin-orbit coupling and no U), keeping their symmetry. They were picked by the potential's energies, as the lowest states of the close polymorphs and of some unlike ones, with samples of the orderings, so some low states are left out. The relaxations used a coarser k-mesh than the final energies and bands. A structure is given by its space group, its conventional cell in Å and degrees, and one atom of each site, with its Wyckoff position and fractional coordinates. Wave vectors and meshes refer to the primitive cell that was calculated, which isn't always the one printed. An atom's neighbours are those within 1.2 times the distance of its nearest, with each distance scaled by the two atoms' covalent radii, and any within the sum of those radii.

F1-1, one ordering of polymorph F1, has 60 atoms in the cell that was calculated.
Its relaxation, from the learned potential's structure, with the volume in Å³/atom, the pressure in GPa, the largest force in eV/Å and the energy in meV/atom above the last step's:
15.706 -0.45 0.209 +1.32
15.394 -0.20 0.209 +1.78
15.694 -0.08 0.379 +0.36
15.723 -0.06 0.245 +0.31
15.809 -0.61 0.155 +0.41
15.498 +0.29 0.222 +0.44
15.719 -0.15 0.144 +0.06
15.733 -0.10 0.281 +0.14
15.726 -0.02 0.063 +0.03
15.767 -0.14 0.076 +0.04
15.754 -0.10 0.045 +0.03
15.754 -0.15 0.049 +0.03
15.755 +0.19 0.027 +0.02
15.829 -0.24 1.050 +0.81
15.772 -0.14 0.119 +0.04
15.771 -0.07 0.043 +0.03
15.755 -0.18 0.027 +0.02
15.442 +0.19 0.026 +0.24
15.685 -0.07 0.056 +0.01
15.683 -0.04 0.025 0.00
Relaxed:
P1; a 8.008, b 10.812, c 11.564, α 73.3, β 84.5, γ 79.2
Cs 0.573 0.512 0.961
Cs 0.601 0.772 0.515
Cs 0.106 0.277 0.018
Cs 0.020 0.800 0.863
Rb 0.304 0.801 0.191
Rb 0.806 0.295 0.692
Rb 0.513 0.309 0.372
Rb 0.041 0.104 0.419
Zn 0.047 0.538 0.704
Zn 0.014 0.450 0.404
Zn 0.766 0.621 0.165
Zn 0.080 0.538 0.179
Zn 0.356 0.460 0.729
Zn 0.617 0.130 0.986
Zn 0.542 0.051 0.211
Zn 0.514 0.955 0.909
Zn 0.266 0.110 0.665
Zn 0.578 0.041 0.682
Zn 0.854 0.964 0.240
Zn 0.127 0.616 0.479
H 0.110 0.019 0.946
H 0.810 0.327 0.202
H 0.409 0.777 0.779
H 0.792 0.263 0.197
H 0.022 0.031 0.973
H 0.389 0.724 0.755
H 0.892 0.491 0.792
H 0.420 0.327 0.869
H 0.200 0.557 0.794
H 0.133 0.389 0.280
H 0.917 0.523 0.094
H 0.362 0.870 0.939
H 0.504 0.199 0.107
H 0.522 0.525 0.691
H 0.770 0.213 0.948
H 0.702 0.759 0.026
H 0.228 0.593 0.090
H 0.601 0.554 0.210
H 0.229 0.879 0.587
H 0.860 0.922 0.594
H 0.629 0.502 0.451
H 0.916 0.863 0.580
H 0.209 0.828 0.560
H 0.543 0.516 0.481
H 0.382 0.005 0.294
H 0.933 0.826 0.372
H 0.696 0.061 0.307
H 0.644 0.900 0.788
H 0.424 0.008 0.605
H 0.865 0.361 0.433
H 0.008 0.679 0.596
H 0.013 0.038 0.198
H 0.293 0.683 0.443
H 0.226 0.243 0.521
H 0.709 0.115 0.587
H 0.091 0.055 0.696
Au 0.415 0.205 0.799
Au 0.705 0.877 0.100
Au 0.925 0.707 0.297
Au 0.208 0.365 0.594
Cs has 11 to 15 H at 2.95–3.56 Å (uncounted ones from 3.60); Rb has 6 to 14 H at 2.81–3.36 Å (uncounted ones from 3.41); Zn has 2 or 3 H at 1.59–1.89 Å; Au has 1 H at 1.74–1.75 Å; H–H contacts of 0.75–0.76 Å.
By those neighbours, the Cs polyhedra share edges and faces with one another and form sheets; the Rb polyhedra share corners, edges and faces with one another and form sheets; the Zn polyhedra share corners with one another and form isolated groups; no two Au share an anion. All the bonds between cations and anions together form a three-dimensional network.

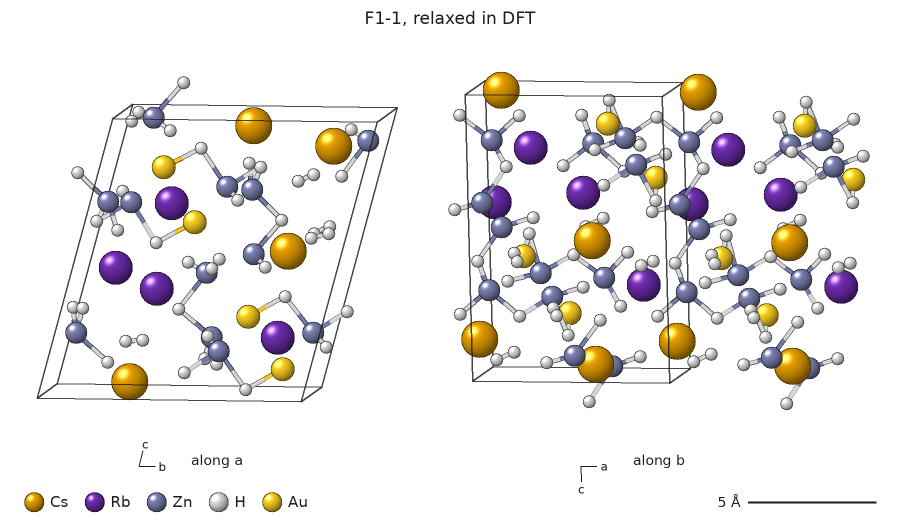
F1-1, relaxed in DFT, seen along a (left) and along b (right), with its conventional cell outlined. The bonds of Cs and Rb are left out.

Volume 15.68 Å³/atom. Energy +0.9 meV/atom above DFT's lowest, where the learned potential had 0.0 above its own lowest of these.
On the final k-mesh, 3×3×2, the largest force is 0.035 eV/Å.
The gap is 0.77 eV, and the smallest direct one 0.90 eV.
The valence top lies at k = (0.333, 0.333, 0.000) in the calculated cell's axes, and is, by the weights at the k-mesh's own edge, 38% Zn p, 32% Au p, 12% Zn s, 6% Zn d and 4% H s. Its inverse masses along x, y and z are 2.45, 2.37 and 5.28 per electron mass.
The conduction bottom lies at k = (0.333, 0.000, 0.000) in the calculated cell's axes, and is, by the weights at the k-mesh's own edge, 27% Au p, 18% Zn p, 10% Zn d, 9% H s and 7% Cs s. Its inverse masses along x, y and z are 1.17, 1.07 and 0.74 per electron mass.
The relaxation and the bands in r²SCAN+rVV10 took 5302 s on 60 CPU cores (Intel(R) Xeon(R) Processor), not counting earlier runs of it.
In our DFT code, on that code's own k-mesh, r²SCAN without rVV10 gives a gap of 0.68 eV and the hybrid with 15.0% exact exchange 1.26 eV. That share is 1/ε∞, with ε∞ = 6.67 from r²SCAN's linear response for a separately relaxed structure of the compound. Adding the shift gives 1.34 eV.
The density of states per eV and atom, smeared by 0.1 eV, against the energy in eV from the valence top. An orbital's share counts only what lies in the atoms' spheres. Energies with no states are left out. Columns: total, H s, Zn p, Zn d, Rb d, Cs d, Au d.
-8.0: 1.34 0.16 0.00 0.94 0.00 0.00 0.02
-7.8: 1.37 0.12 0.01 1.01 0.00 0.00 0.04
-7.6: 1.85 0.09 0.01 1.56 0.00 0.00 0.04
-7.4: 1.92 0.06 0.00 1.68 0.00 0.00 0.04
-7.2: 1.39 0.04 0.00 1.21 0.00 0.00 0.02
-7.0: 1.01 0.02 0.00 0.89 0.00 0.00 0.01
-6.8: 0.44 0.02 0.00 0.33 0.00 0.00 0.01
-6.6: 0.19 0.01 0.00 0.10 0.00 0.00 0.02
-6.4: 0.21 0.02 0.00 0.08 0.00 0.00 0.03
-6.2: 0.16 0.01 0.00 0.05 0.00 0.00 0.04
-6.0: 0.21 0.01 0.01 0.06 0.00 0.00 0.08
-5.8: 0.21 0.01 0.01 0.05 0.00 0.00 0.08
-5.6: 0.20 0.01 0.01 0.03 0.00 0.00 0.09
-5.4: 0.29 0.02 0.01 0.03 0.00 0.00 0.15
-5.2: 0.47 0.03 0.01 0.04 0.00 0.00 0.25
-5.0: 0.52 0.03 0.02 0.04 0.00 0.00 0.30
-4.8: 0.31 0.01 0.01 0.02 0.00 0.00 0.20
-4.6: 0.47 0.02 0.01 0.03 0.00 0.00 0.30
-4.4: 0.57 0.02 0.01 0.03 0.00 0.00 0.36
-4.2: 0.41 0.03 0.01 0.02 0.00 0.00 0.24
-4.0: 0.38 0.05 0.02 0.04 0.00 0.00 0.13
-3.8: 0.24 0.03 0.02 0.02 0.00 0.00 0.06
-3.6: 0.03 0.01 0.00 0.00 0.00 0.00 0.01
-3.4: 0.17 0.03 0.02 0.02 0.00 0.00 0.03
-3.2: 0.35 0.06 0.04 0.03 0.00 0.00 0.04
-3.0: 0.48 0.11 0.06 0.05 0.00 0.00 0.04
-2.8: 0.41 0.10 0.05 0.04 0.00 0.00 0.03
-2.6: 0.20 0.05 0.02 0.02 0.00 0.00 0.01
-2.4: 0.16 0.03 0.02 0.01 0.00 0.00 0.02
-2.2: 0.21 0.03 0.03 0.01 0.00 0.00 0.03
-2.0: 0.07 0.01 0.01 0.00 0.00 0.00 0.01
-1.8: 0.21 0.03 0.03 0.01 0.00 0.00 0.02
-1.6: 0.08 0.01 0.01 0.01 0.00 0.00 0.01
-1.4: 0.05 0.01 0.01 0.00 0.00 0.00 0.00
-1.2: 0.05 0.00 0.01 0.00 0.00 0.00 0.00
-1.0: 0.03 0.00 0.01 0.00 0.00 0.00 0.00
-0.8: 0.03 0.00 0.01 0.00 0.00 0.00 0.00
-0.6: 0.04 0.00 0.01 0.00 0.00 0.00 0.00
-0.4: 0.03 0.00 0.01 0.00 0.00 0.00 0.00
-0.2: 0.04 0.00 0.01 0.00 0.00 0.00 0.00
0.0: 0.04 0.00 0.01 0.00 0.00 0.00 0.00
0.6: 0.01 0.00 0.00 0.00 0.00 0.00 0.00
0.8: 0.07 0.00 0.00 0.00 0.00 0.00 0.00
1.0: 0.16 0.01 0.01 0.01 0.00 0.00 0.01
1.2: 0.14 0.00 0.01 0.00 0.00 0.00 0.01
1.4: 0.06 0.00 0.01 0.00 0.00 0.00 0.00
1.6: 0.11 0.00 0.01 0.00 0.00 0.00 0.01
1.8: 0.12 0.00 0.01 0.00 0.00 0.00 0.01
2.0: 0.15 0.00 0.01 0.00 0.00 0.00 0.01
2.2: 0.13 0.00 0.01 0.00 0.00 0.00 0.01
2.4: 0.17 0.01 0.01 0.00 0.00 0.01 0.01
2.6: 0.27 0.01 0.01 0.01 0.01 0.02 0.01
2.8: 0.32 0.01 0.02 0.01 0.01 0.02 0.01
3.0: 0.35 0.01 0.02 0.01 0.01 0.02 0.01
3.2: 0.38 0.01 0.02 0.01 0.01 0.02 0.01
3.4: 0.37 0.01 0.02 0.01 0.01 0.02 0.01
3.6: 0.39 0.01 0.02 0.01 0.01 0.03 0.01
3.8: 0.39 0.01 0.02 0.01 0.02 0.03 0.01
4.0: 0.37 0.01 0.02 0.01 0.02 0.03 0.01
4.2: 0.41 0.02 0.02 0.01 0.02 0.04 0.01
4.4: 0.42 0.02 0.02 0.01 0.02 0.04 0.01
4.6: 0.43 0.02 0.02 0.01 0.02 0.04 0.01
4.8: 0.44 0.02 0.02 0.01 0.02 0.05 0.01
5.0: 0.47 0.02 0.02 0.01 0.03 0.05 0.01
5.2: 0.45 0.02 0.02 0.01 0.03 0.05 0.01
5.4: 0.43 0.02 0.02 0.01 0.03 0.04 0.01
5.6: 0.42 0.02 0.02 0.01 0.03 0.05 0.01
5.8: 0.40 0.02 0.02 0.01 0.03 0.05 0.01
6.0: 0.44 0.02 0.02 0.01 0.03 0.05 0.01
6.2: 0.40 0.02 0.02 0.01 0.03 0.05 0.01
6.4: 0.46 0.02 0.02 0.01 0.04 0.05 0.01
6.6: 0.50 0.02 0.02 0.01 0.05 0.06 0.01
6.8: 0.52 0.03 0.02 0.01 0.06 0.06 0.01
7.0: 0.50 0.03 0.02 0.01 0.06 0.06 0.01
7.2: 0.51 0.03 0.02 0.01 0.06 0.06 0.01
7.4: 0.48 0.02 0.02 0.01 0.07 0.05 0.01

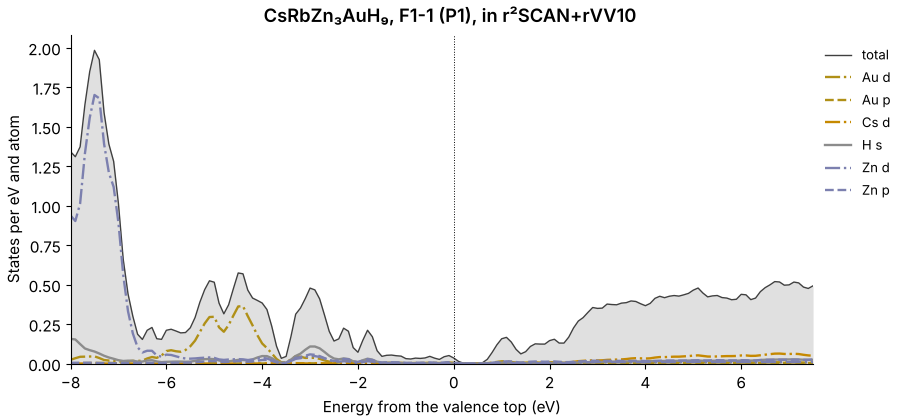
Density of states of F1-1, smeared by 0.1 eV. The gap on the k-mesh is 0.77 eV. The valence top has most weight on Zn p, and the conduction bottom on Au p. No bands along a path were calculated for this cell of 60 atoms.

F1-21, an ordering of polymorph F1, has 60 atoms in the cell that was calculated.
Relaxed:
P1; a 7.990, b 10.825, c 11.610, α 73.1, β 84.2, γ 78.9
Cs 0.304 0.796 0.193
Cs 0.579 0.508 0.957
Cs 0.116 0.269 0.024
Cs 0.027 0.798 0.864
Rb 0.814 0.292 0.697
Rb 0.518 0.315 0.376
Rb 0.038 0.103 0.423
Rb 0.584 0.782 0.512
Zn 0.048 0.531 0.712
Zn 0.009 0.448 0.407
Zn 0.766 0.620 0.159
Zn 0.077 0.532 0.182
Zn 0.363 0.464 0.721
Zn 0.620 0.128 0.986
Zn 0.539 0.055 0.212
Zn 0.521 0.957 0.906
Zn 0.274 0.109 0.665
Zn 0.588 0.043 0.680
Zn 0.847 0.960 0.246
Zn 0.109 0.616 0.486
H 0.119 0.011 0.952
H 0.812 0.325 0.202
H 0.426 0.777 0.772
H 0.794 0.260 0.198
H 0.031 0.023 0.981
H 0.405 0.723 0.750
H 0.910 0.472 0.810
H 0.424 0.332 0.863
H 0.208 0.562 0.786
H 0.125 0.384 0.285
H 0.919 0.520 0.092
H 0.370 0.871 0.930
H 0.506 0.200 0.105
H 0.530 0.528 0.678
H 0.777 0.209 0.951
H 0.705 0.761 0.024
H 0.231 0.579 0.093
H 0.604 0.549 0.201
H 0.222 0.879 0.595
H 0.848 0.918 0.587
H 0.611 0.546 0.420
H 0.903 0.859 0.573
H 0.206 0.827 0.568
H 0.524 0.556 0.451
H 0.376 0.013 0.294
H 0.910 0.818 0.379
H 0.690 0.061 0.310
H 0.656 0.904 0.786
H 0.434 0.008 0.604
H 0.856 0.362 0.439
H 0.981 0.669 0.606
H 0.009 0.031 0.208
H 0.268 0.693 0.458
H 0.228 0.241 0.522
H 0.718 0.119 0.585
H 0.101 0.053 0.699
Au 0.422 0.208 0.797
Au 0.704 0.877 0.102
Au 0.915 0.702 0.300
Au 0.209 0.364 0.593
Cs has 8 to 15 H at 2.95–3.57 Å (uncounted ones from 3.58); Rb has 6 to 15 H at 2.82–3.44 Å (uncounted ones from 3.52); Zn has 2 or 3 H at 1.58–1.87 Å; Au has 1 H at 1.74–1.75 Å; H–H contacts of 0.75–0.76 Å.
By those neighbours, the Cs polyhedra share corners, edges and faces with one another and form sheets; the Rb polyhedra share corners, edges and faces with one another and form sheets; the Zn polyhedra share corners with one another and form isolated groups; no two Au share an anion. All the bonds between cations and anions together form a three-dimensional network.
Volume 15.70 Å³/atom. Energy +3.0 meV/atom above DFT's lowest, where the learned potential had +2.2 above its own lowest of these.
On the final k-mesh, 3×3×2, the largest force is 0.032 eV/Å.
The gap is 0.73 eV, and the smallest direct one 0.87 eV.
The valence top lies at k = (0.333, 0.333, 0.000) in the calculated cell's axes, and is, by the weights at the k-mesh's own edge, 38% Zn p, 32% Au p, 12% Zn s, 6% Zn d and 3% H s. Its inverse masses along x, y and z are 2.50, 2.37 and 5.52 per electron mass.
The conduction bottom lies at k = (0.333, 0.000, 0.000) in the calculated cell's axes, and is, by the weights at the k-mesh's own edge, 28% Au p, 17% Zn p, 10% Zn d, 9% H s and 7% Rb s. Its inverse masses along x, y and z are 1.26, 1.03 and 0.69 per electron mass.
The relaxation and the bands in r²SCAN+rVV10 took 17889 s on 60 CPU cores (Intel(R) Xeon(R) Processor).
In our DFT code, on that code's own k-mesh, r²SCAN without rVV10 gives a gap of 0.61 eV and the hybrid with 15.0% exact exchange 1.18 eV. That share is 1/ε∞, with ε∞ = 6.67 from r²SCAN's linear response for a separately relaxed structure of the compound. Adding the shift gives 1.30 eV.

F1-53, an ordering of polymorph F1, has 60 atoms in the cell that was calculated.
Relaxed:
P1; a 8.020, b 10.785, c 11.584, α 73.2, β 84.0, γ 78.7
Cs 0.810 0.291 0.696
Cs 0.511 0.319 0.372
Cs 0.051 0.077 0.426
Cs 0.110 0.266 0.016
Rb 0.321 0.784 0.196
Rb 0.585 0.490 0.962
Rb 0.605 0.786 0.524
Rb 0.049 0.792 0.878
Zn 0.039 0.546 0.706
Zn 0.011 0.448 0.400
Zn 0.779 0.621 0.142
Zn 0.089 0.533 0.176
Zn 0.352 0.475 0.718
Zn 0.607 0.133 0.988
Zn 0.542 0.040 0.213
Zn 0.509 0.964 0.907
Zn 0.260 0.112 0.671
Zn 0.572 0.042 0.680
Zn 0.853 0.958 0.233
Zn 0.110 0.619 0.477
H 0.072 0.029 0.928
H 0.821 0.322 0.198
H 0.442 0.759 0.807
H 0.801 0.259 0.191
H 0.987 0.036 0.961
H 0.421 0.708 0.781
H 0.896 0.496 0.804
H 0.414 0.345 0.859
H 0.197 0.578 0.780
H 0.132 0.384 0.279
H 0.938 0.522 0.080
H 0.352 0.885 0.943
H 0.485 0.190 0.113
H 0.518 0.540 0.674
H 0.756 0.221 0.964
H 0.720 0.761 0.009
H 0.248 0.581 0.091
H 0.616 0.552 0.181
H 0.248 0.852 0.623
H 0.878 0.906 0.640
H 0.619 0.575 0.402
H 0.927 0.845 0.626
H 0.231 0.799 0.598
H 0.532 0.584 0.433
H 0.396 0.981 0.303
H 0.907 0.819 0.370
H 0.699 0.059 0.299
H 0.634 0.905 0.789
H 0.416 0.013 0.604
H 0.857 0.366 0.428
H 0.976 0.677 0.592
H 0.021 0.021 0.190
H 0.264 0.701 0.447
H 0.200 0.244 0.529
H 0.708 0.105 0.583
H 0.097 0.043 0.710
Au 0.414 0.215 0.796
Au 0.708 0.877 0.090
Au 0.919 0.702 0.289
Au 0.201 0.370 0.594
Cs has 8 to 14 H at 2.91–3.55 Å (uncounted ones from 3.53); Rb has 7 to 14 H at 2.80–3.38 Å (uncounted ones from 3.41); Zn has 2 or 3 H at 1.59–1.88 Å; Au has 1 H at 1.74–1.75 Å; H–H contacts of 0.75 Å.
By those neighbours, the Cs polyhedra share corners, edges and faces with one another and form sheets; the Rb polyhedra share corners, edges and faces with one another and form sheets; the Zn polyhedra share corners with one another and form isolated groups; no two Au share an anion. All the bonds between cations and anions together form a three-dimensional network.
Volume 15.66 Å³/atom. Energy +4.3 meV/atom above DFT's lowest, where the learned potential had +3.6 above its own lowest of these.
On the final k-mesh, 3×3×2, the largest force is 0.034 eV/Å.
The gap is 0.77 eV, and the smallest direct one 0.87 eV.
The valence top lies at k = (0.333, 0.333, 0.000) in the calculated cell's axes, and is, by the weights at the k-mesh's own edge, 38% Zn p, 32% Au p, 12% Zn s, 6% Zn d and 3% H s. Its inverse masses along x, y and z are 2.57, 2.46 and 5.63 per electron mass.
The conduction bottom lies at k = (0.333, 0.000, 0.000) in the calculated cell's axes, and is, by the weights at the k-mesh's own edge, 27% Au p, 17% Zn p, 10% Zn d, 9% H s and 8% Cs s. Its inverse masses along x, y and z are 1.29, 0.81 and 0.56 per electron mass.
The relaxation and the bands in r²SCAN+rVV10 took 16330 s on 60 CPU cores (Intel(R) Xeon(R) Processor).
In our DFT code, on that code's own k-mesh, r²SCAN without rVV10 gives a gap of 0.64 eV and the hybrid with 15.0% exact exchange 1.21 eV. That share is 1/ε∞, with ε∞ = 6.67 from r²SCAN's linear response for a separately relaxed structure of the compound. Adding the shift gives 1.34 eV.

F1-9, an ordering of polymorph F1, has 60 atoms in the cell that was calculated.
Its relaxation, from the learned potential's structure, with the volume in Å³/atom, the pressure in GPa, the largest force in eV/Å and the energy in meV/atom above the last step's:
15.744 -0.41 0.208 +1.36
16.061 -0.79 0.215 +1.62
15.721 -0.03 0.187 +0.48
15.752 0.00 0.267 +0.34
15.760 -0.04 0.484 +0.39
15.755 -0.17 0.403 +0.66
15.745 -0.17 0.515 +0.52
15.756 -0.08 0.561 +0.44
15.778 -0.10 0.688 +0.32
15.759 -0.04 0.890 +0.87
15.748 -0.06 0.511 +0.23
15.725 +0.03 0.153 +0.09
15.766 -0.07 0.154 +0.03
15.769 -0.01 0.133 +0.03
15.790 -0.15 0.048 +0.01
15.762 -0.57 0.058 +0.01
15.624 -0.04 1.893 +2.26
15.743 -0.05 0.059 +0.03
15.747 -0.04 0.041 +0.01
15.757 -0.04 0.066 0.00
15.760 +0.15 0.049 0.00
15.778 +0.07 0.096 +0.02
15.776 +0.08 0.039 0.00
15.781 -0.08 0.026 0.00
Relaxed:
P1; a 8.017, b 10.818, c 11.622, α 73.2, β 84.5, γ 79.3
Cs 0.505 0.315 0.368
Cs 0.048 0.079 0.427
Cs 0.605 0.784 0.524
Cs 0.113 0.266 0.017
Rb 0.322 0.785 0.195
Rb 0.806 0.295 0.691
Rb 0.594 0.483 0.962
Rb 0.050 0.792 0.878
Zn 0.039 0.545 0.703
Zn 0.006 0.451 0.403
Zn 0.778 0.622 0.143
Zn 0.086 0.530 0.179
Zn 0.351 0.472 0.722
Zn 0.618 0.133 0.980
Zn 0.548 0.046 0.204
Zn 0.511 0.963 0.905
Zn 0.255 0.116 0.671
Zn 0.568 0.048 0.680
Zn 0.858 0.958 0.232
Zn 0.115 0.622 0.477
H 0.090 0.017 0.940
H 0.820 0.322 0.196
H 0.440 0.752 0.815
H 0.801 0.259 0.190
H 0.002 0.026 0.969
H 0.420 0.702 0.788
H 0.890 0.492 0.794
H 0.413 0.341 0.862
H 0.195 0.573 0.783
H 0.122 0.382 0.283
H 0.935 0.522 0.081
H 0.354 0.884 0.942
H 0.505 0.196 0.103
H 0.521 0.531 0.681
H 0.770 0.219 0.947
H 0.721 0.762 0.008
H 0.248 0.575 0.097
H 0.614 0.554 0.181
H 0.239 0.855 0.630
H 0.874 0.908 0.643
H 0.611 0.556 0.409
H 0.925 0.848 0.628
H 0.220 0.800 0.609
H 0.522 0.570 0.435
H 0.392 0.996 0.288
H 0.921 0.820 0.366
H 0.703 0.057 0.297
H 0.630 0.907 0.785
H 0.409 0.020 0.603
H 0.850 0.370 0.435
H 0.987 0.681 0.591
H 0.022 0.025 0.190
H 0.271 0.701 0.446
H 0.198 0.247 0.528
H 0.705 0.112 0.585
H 0.089 0.051 0.711
Au 0.414 0.215 0.796
Au 0.711 0.878 0.088
Au 0.923 0.704 0.288
Au 0.199 0.372 0.594
Cs has 10 to 15 H at 2.91–3.50 Å (uncounted ones from 3.54); Rb has 6 to 13 H at 2.81–3.36 Å (uncounted ones from 3.39); Zn has 2 or 3 H at 1.59–1.88 Å; Au has 1 H at 1.73–1.75 Å; H–H contacts of 0.75 Å.
By those neighbours, the Cs polyhedra share corners, edges and faces with one another and form sheets; the Rb polyhedra share corners, edges and faces with one another and form chains; the Zn polyhedra share corners with one another and form isolated groups; no two Au share an anion. All the bonds between cations and anions together form a three-dimensional network.

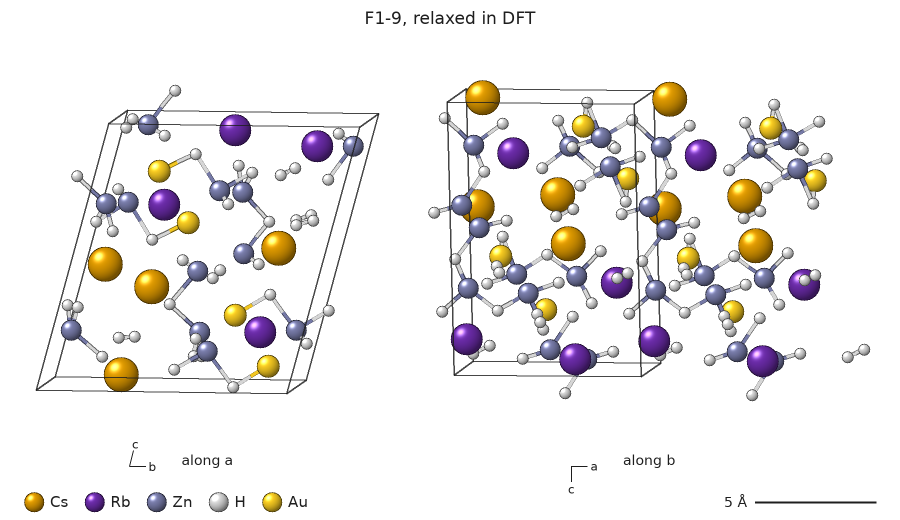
F1-9, relaxed in DFT, seen along a (left) and along b (right), with its conventional cell outlined. The bonds of Cs and Rb are left out.

Volume 15.78 Å³/atom. Energy +1.6 meV/atom above DFT's lowest, where the learned potential had +0.9 above its own lowest of these.
On the final k-mesh, 3×3×2, the largest force is 0.034 eV/Å.
The gap is 0.80 eV, and the smallest direct one 0.90 eV.
The valence top lies at k = (0.333, 0.333, 0.000) in the calculated cell's axes, and is, by the weights at the k-mesh's own edge, 38% Zn p, 32% Au p, 12% Zn s, 6% Zn d and 4% H s. Its inverse masses along x, y and z are 2.50, 2.46 and 5.43 per electron mass.
The conduction bottom lies at k = (0.333, 0.000, 0.000) in the calculated cell's axes, and is, by the weights at the k-mesh's own edge, 28% Au p, 18% Zn p, 10% Zn d, 10% H s and 7% Cs s. Its inverse masses along x, y and z are 1.18, 0.92 and 0.69 per electron mass.
The relaxation and the bands in r²SCAN+rVV10 took 12710 s on 60 CPU cores (Intel(R) Xeon(R) Processor).
In our DFT code, on that code's own k-mesh, r²SCAN without rVV10 gives a gap of 0.70 eV and the hybrid with 15.0% exact exchange 1.27 eV. That share is 1/ε∞, with ε∞ = 6.67 from r²SCAN's linear response for a separately relaxed structure of the compound. Adding the shift gives 1.37 eV.
The density of states per eV and atom, smeared by 0.1 eV, against the energy in eV from the valence top. An orbital's share counts only what lies in the atoms' spheres. Energies with no states are left out. Columns: total, H s, Zn p, Zn d, Rb d, Cs d, Au d.
-8.0: 1.38 0.17 0.00 0.96 0.00 0.00 0.02
-7.8: 1.35 0.12 0.01 1.00 0.00 0.00 0.04
-7.6: 1.84 0.09 0.01 1.54 0.00 0.00 0.04
-7.4: 1.94 0.06 0.00 1.70 0.00 0.00 0.04
-7.2: 1.38 0.03 0.00 1.20 0.00 0.00 0.02
-7.0: 1.03 0.02 0.00 0.91 0.00 0.00 0.01
-6.8: 0.45 0.02 0.00 0.34 0.00 0.00 0.01
-6.6: 0.19 0.01 0.00 0.10 0.00 0.00 0.02
-6.4: 0.21 0.02 0.00 0.08 0.00 0.00 0.03
-6.2: 0.16 0.01 0.00 0.05 0.00 0.00 0.04
-6.0: 0.21 0.01 0.01 0.06 0.00 0.00 0.08
-5.8: 0.21 0.01 0.01 0.05 0.00 0.00 0.08
-5.6: 0.19 0.01 0.01 0.03 0.00 0.00 0.08
-5.4: 0.29 0.02 0.01 0.03 0.00 0.00 0.14
-5.2: 0.47 0.03 0.01 0.04 0.00 0.00 0.25
-5.0: 0.51 0.03 0.02 0.04 0.00 0.00 0.29
-4.8: 0.32 0.01 0.01 0.02 0.00 0.00 0.20
-4.6: 0.46 0.02 0.01 0.03 0.00 0.00 0.29
-4.4: 0.58 0.02 0.01 0.03 0.00 0.00 0.37
-4.2: 0.42 0.03 0.01 0.02 0.00 0.00 0.25
-4.0: 0.39 0.05 0.02 0.04 0.00 0.00 0.13
-3.8: 0.25 0.04 0.02 0.02 0.00 0.00 0.07
-3.6: 0.03 0.01 0.00 0.00 0.00 0.00 0.01
-3.4: 0.15 0.02 0.02 0.01 0.00 0.00 0.02
-3.2: 0.36 0.06 0.04 0.03 0.00 0.00 0.04
-3.0: 0.48 0.11 0.06 0.05 0.00 0.00 0.04
-2.8: 0.42 0.10 0.05 0.04 0.00 0.00 0.03
-2.6: 0.20 0.05 0.02 0.02 0.00 0.00 0.01
-2.4: 0.16 0.03 0.02 0.01 0.00 0.00 0.02
-2.2: 0.20 0.03 0.03 0.01 0.00 0.00 0.02
-2.0: 0.07 0.01 0.01 0.01 0.00 0.00 0.01
-1.8: 0.21 0.03 0.03 0.01 0.00 0.00 0.02
-1.6: 0.08 0.01 0.01 0.01 0.00 0.00 0.01
-1.4: 0.06 0.01 0.01 0.00 0.00 0.00 0.00
-1.2: 0.05 0.00 0.01 0.00 0.00 0.00 0.00
-1.0: 0.03 0.00 0.00 0.00 0.00 0.00 0.00
-0.8: 0.04 0.00 0.01 0.00 0.00 0.00 0.00
-0.6: 0.04 0.00 0.01 0.00 0.00 0.00 0.00
-0.4: 0.03 0.00 0.01 0.00 0.00 0.00 0.00
-0.2: 0.04 0.00 0.01 0.00 0.00 0.00 0.00
0.0: 0.03 0.00 0.01 0.00 0.00 0.00 0.00
0.8: 0.07 0.00 0.00 0.00 0.00 0.00 0.00
1.0: 0.16 0.01 0.01 0.01 0.00 0.00 0.01
1.2: 0.14 0.00 0.01 0.00 0.00 0.00 0.01
1.4: 0.06 0.00 0.01 0.00 0.00 0.00 0.00
1.6: 0.11 0.00 0.01 0.00 0.00 0.00 0.01
1.8: 0.12 0.00 0.01 0.00 0.00 0.00 0.01
2.0: 0.15 0.00 0.01 0.00 0.00 0.00 0.01
2.2: 0.15 0.00 0.01 0.00 0.00 0.00 0.01
2.4: 0.15 0.00 0.01 0.00 0.00 0.01 0.00
2.6: 0.26 0.01 0.01 0.01 0.01 0.01 0.01
2.8: 0.34 0.01 0.02 0.01 0.01 0.02 0.01
3.0: 0.37 0.01 0.02 0.01 0.01 0.02 0.01
3.2: 0.38 0.01 0.02 0.01 0.01 0.03 0.01
3.4: 0.38 0.01 0.02 0.01 0.01 0.03 0.01
3.6: 0.38 0.01 0.02 0.01 0.01 0.03 0.01
3.8: 0.39 0.01 0.02 0.01 0.02 0.03 0.01
4.0: 0.40 0.02 0.02 0.01 0.02 0.04 0.01
4.2: 0.40 0.02 0.02 0.01 0.02 0.04 0.01
4.4: 0.42 0.02 0.02 0.01 0.02 0.04 0.01
4.6: 0.43 0.02 0.02 0.01 0.02 0.04 0.01
4.8: 0.44 0.02 0.02 0.01 0.02 0.05 0.01
5.0: 0.43 0.02 0.02 0.01 0.02 0.05 0.01
5.2: 0.44 0.02 0.02 0.01 0.03 0.04 0.01
5.4: 0.42 0.02 0.02 0.01 0.03 0.04 0.01
5.6: 0.41 0.02 0.02 0.01 0.03 0.04 0.01
5.8: 0.42 0.02 0.02 0.01 0.03 0.05 0.01
6.0: 0.42 0.02 0.02 0.01 0.04 0.05 0.01
6.2: 0.44 0.02 0.02 0.01 0.04 0.05 0.01
6.4: 0.48 0.02 0.02 0.01 0.05 0.06 0.01
6.6: 0.50 0.02 0.02 0.01 0.05 0.06 0.01
6.8: 0.52 0.03 0.02 0.01 0.06 0.06 0.01
7.0: 0.52 0.03 0.02 0.01 0.06 0.06 0.01
7.2: 0.52 0.02 0.03 0.01 0.07 0.06 0.01
7.4: 0.50 0.02 0.03 0.01 0.07 0.06 0.01

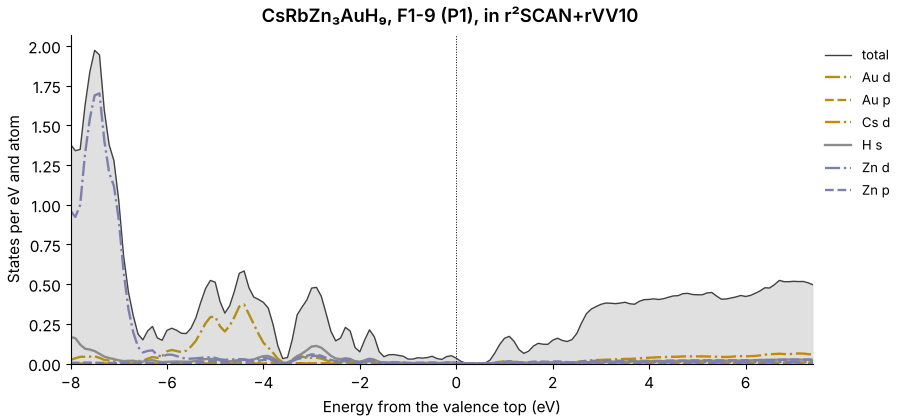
Density of states of F1-9, smeared by 0.1 eV. The gap on the k-mesh is 0.80 eV. The valence top has most weight on Zn p, and the conduction bottom on Au p. No bands along a path were calculated for this cell of 60 atoms.

S102, an ordered state, has 30 atoms in the cell that was calculated.
Relaxed:
P1; a 7.074, b 7.827, c 9.401, α 86.8, β 73.2, γ 87.7
Cs 0.208 0.688 0.585
Cs 0.587 0.249 0.510
Rb 0.897 0.210 0.009
Rb 0.891 0.727 0.078
Zn 0.362 0.950 0.839
Zn 0.602 0.703 0.798
Zn 0.346 0.487 0.931
Zn 0.435 0.987 0.253
Zn 0.444 0.448 0.166
Zn 0.188 0.230 0.293
H 0.885 0.389 0.697
H 0.872 0.784 0.404
H 0.944 0.036 0.584
H 0.979 0.776 0.361
H 0.959 0.324 0.656
H 0.866 0.991 0.645
H 0.529 0.864 0.685
H 0.516 0.524 0.748
H 0.145 0.963 0.819
H 0.265 0.070 0.407
H 0.270 0.411 0.346
H 0.651 0.978 0.273
H 0.463 0.162 0.831
H 0.827 0.700 0.791
H 0.138 0.486 0.892
H 0.341 0.771 0.261
H 0.964 0.226 0.300
H 0.652 0.449 0.205
Au 0.403 0.168 0.023
Au 0.392 0.767 0.069
Cs has 12 or 14 H at 2.83–3.39 Å; Rb has 7 H at 2.78–3.29 Å; Zn has 2 or 3 H at 1.57–1.83 Å; Au has 1 H at 1.74 Å; H–H contacts of 0.75 Å.
By those neighbours, the Cs polyhedra share edges with one another and form sheets; the Rb polyhedra share edges with one another and form chains; the Zn polyhedra share corners with one another and form isolated groups; no two Au share an anion. All the bonds between cations and anions together form a three-dimensional network.
Volume 16.58 Å³/atom. Energy +3.9 meV/atom above DFT's lowest, where the learned potential had +3.3 above its own lowest of these.
On the final k-mesh, 4×3×3, the largest force is 0.033 eV/Å.
The gap is 0.77 eV, and the smallest direct one 0.81 eV.
The valence top lies at U, off the k-mesh, whose own highest filled level is 34% Zn p, 24% Au p, 11% Zn s, 9% H s and 8% Au d. At U the inverse masses along x, y and z are 0.36, 11.39 and 0.63 per electron mass.
The conduction bottom lies at R, off the k-mesh, whose own lowest empty level is 29% Au p, 17% Zn p, 12% H s, 11% Zn d and 11% Rb s. At R the inverse masses along x, y and z are 0.24, 11.68 and -0.04 per electron mass.
The relaxation and the bands in r²SCAN+rVV10 took 66.18 CPU core-hours.
In our DFT code, on that code's own k-mesh, r²SCAN without rVV10 gives a gap of 0.81 eV and the hybrid with 15.0% exact exchange 1.42 eV. That share is 1/ε∞, with ε∞ = 6.67 from r²SCAN's linear response for a separately relaxed structure of the compound. Adding the shift gives 1.39 eV.

S11, an ordered state, has 60 atoms in the cell that was calculated.
Its relaxation, from the learned potential's structure, with the volume in Å³/atom, the pressure in GPa, the largest force in eV/Å and the energy in meV/atom above the last step's:
15.786 -0.49 0.188 +1.30
15.472 +0.05 0.193 +1.82
15.724 -0.05 0.120 +0.31
15.721 +0.07 0.112 +0.18
15.743 -0.08 0.232 +0.27
15.751 -0.10 0.156 +0.08
15.741 +0.56 0.095 +0.06
15.902 -0.29 0.900 +1.30
15.883 -0.12 0.356 +0.42
15.880 -0.12 0.497 +0.37
15.965 -0.26 0.414 +0.28
16.003 -0.28 0.207 +0.36
15.889 -0.07 0.411 +0.17
15.863 -0.14 0.661 +0.36
15.864 -0.21 0.327 +0.13
15.822 -0.05 0.262 +0.11
15.816 +0.73 0.243 +0.10
15.741 -0.02 0.096 +0.06
15.428 +0.35 0.100 +0.59
15.807 -0.08 0.743 +0.33
15.854 -0.17 0.263 +0.14
15.857 +0.45 0.119 +0.02
16.145 -0.37 0.323 +0.63
16.050 -0.33 0.644 +0.45
16.087 -0.42 0.763 +0.68
16.106 -0.33 0.361 +0.48
16.076 -0.41 0.214 +0.29
15.900 -0.16 0.234 +0.14
15.852 -0.05 0.140 +0.06
15.901 -0.12 0.076 +0.01
15.897 -0.02 0.038 0.00
Relaxed:
P1; a 8.052, b 10.618, c 11.942, α 74.8, β 83.1, γ 75.9
Cs 0.003 0.814 0.868
Cs 0.099 0.265 0.023
Cs 0.566 0.503 0.971
Cs 0.050 0.062 0.437
Rb 0.282 0.804 0.199
Rb 0.807 0.287 0.694
Rb 0.639 0.740 0.587
Rb 0.497 0.345 0.375
Zn 0.030 0.550 0.702
Zn 0.990 0.449 0.415
Zn 0.753 0.622 0.168
Zn 0.066 0.535 0.198
Zn 0.341 0.463 0.729
Zn 0.615 0.132 0.976
Zn 0.498 0.083 0.185
Zn 0.503 0.952 0.916
Zn 0.280 0.107 0.666
Zn 0.591 0.017 0.700
Zn 0.793 0.972 0.249
Zn 0.090 0.622 0.482
H 0.104 0.988 0.991
H 0.800 0.327 0.211
H 0.400 0.768 0.806
H 0.788 0.260 0.210
H 0.015 0.004 0.020
H 0.381 0.715 0.782
H 0.865 0.514 0.780
H 0.404 0.334 0.865
H 0.178 0.569 0.789
H 0.119 0.386 0.297
H 0.919 0.514 0.110
H 0.346 0.878 0.952
H 0.497 0.225 0.080
H 0.507 0.522 0.689
H 0.776 0.203 0.936
H 0.697 0.753 0.031
H 0.220 0.586 0.116
H 0.589 0.557 0.206
H 0.443 0.885 0.384
H 0.252 0.843 0.621
H 0.609 0.573 0.430
H 0.230 0.789 0.600
H 0.396 0.831 0.416
H 0.517 0.589 0.452
H 0.309 0.065 0.227
H 0.843 0.841 0.383
H 0.619 0.087 0.295
H 0.628 0.871 0.804
H 0.444 0.993 0.614
H 0.845 0.361 0.446
H 0.990 0.697 0.601
H 0.958 0.037 0.213
H 0.248 0.692 0.437
H 0.229 0.236 0.528
H 0.756 0.053 0.624
H 0.110 0.052 0.706
Au 0.417 0.206 0.796
Au 0.683 0.880 0.102
Au 0.881 0.711 0.311
Au 0.196 0.367 0.596
Cs has 10 or 12 H at 2.94–3.53 Å (uncounted ones from 3.53); Rb has 6 to 14 H at 2.71–3.24 Å; Zn has 2 or 3 H at 1.58–1.87 Å; Au has 1 H at 1.74–1.75 Å; H–H contacts of 0.75 Å.
By those neighbours, the Cs polyhedra share corners, edges and faces with one another and form a three-dimensional network; the Rb polyhedra share corners and edges with one another and form isolated groups; the Zn polyhedra share corners with one another and form isolated groups; no two Au share an anion. All the bonds between cations and anions together form a three-dimensional network.

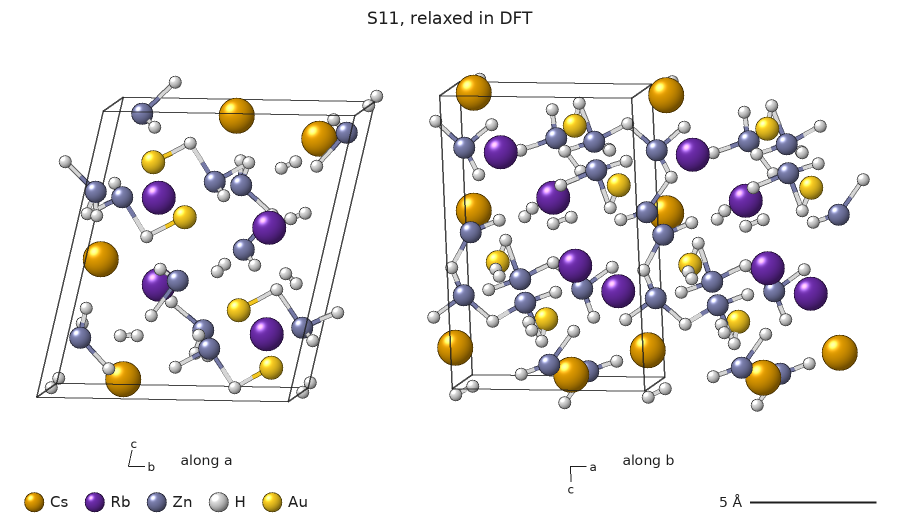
S11, relaxed in DFT, seen along a (left) and along b (right), with its conventional cell outlined. The bonds of Cs and Rb are left out.

Volume 15.90 Å³/atom. Energy +1.7 meV/atom above DFT's lowest, where the learned potential had +1.1 above its own lowest of these.
On the final k-mesh, 3×3×2, the largest force is 0.033 eV/Å.
The gap is 0.88 eV, and direct.
The valence top lies at k = (0.000, 0.000, 0.000) in the calculated cell's axes, and is, by the weights at the k-mesh's own edge, 38% Zn p, 33% Au p, 11% Zn s, 6% Zn d and 4% H s. Its inverse masses along x, y and z are 1.92, 3.49 and 5.67 per electron mass.
The conduction bottom lies at k = (0.000, 0.000, 0.000) in the calculated cell's axes, and is, by the weights at the k-mesh's own edge, 31% Au d, 23% Zn p, 20% Zn s, 6% Au p and 4% Zn d. Its inverse masses along x, y and z are 2.17, 3.25 and 6.83 per electron mass.
The relaxation and the bands in r²SCAN+rVV10 took 8276 s on 60 CPU cores (Intel(R) Xeon(R) Processor), not counting earlier runs of it.
In our DFT code, on that code's own k-mesh, r²SCAN without rVV10 gives a gap of 0.76 eV and the hybrid with 15.0% exact exchange 1.33 eV. That share is 1/ε∞, with ε∞ = 6.67 from r²SCAN's linear response for a separately relaxed structure of the compound. Adding the shift gives 1.46 eV.
The density of states per eV and atom, smeared by 0.1 eV, against the energy in eV from the valence top. An orbital's share counts only what lies in the atoms' spheres. Energies with no states are left out. Columns: total, H s, Zn p, Zn d, Rb d, Cs d, Au d.
-8.0: 1.20 0.15 0.00 0.83 0.00 0.00 0.02
-7.8: 1.34 0.12 0.01 0.99 0.00 0.00 0.04
-7.6: 1.79 0.09 0.01 1.50 0.00 0.00 0.04
-7.4: 1.91 0.07 0.00 1.66 0.00 0.00 0.04
-7.2: 1.60 0.04 0.00 1.42 0.00 0.00 0.02
-7.0: 1.14 0.02 0.00 1.00 0.00 0.00 0.01
-6.8: 0.45 0.02 0.00 0.34 0.00 0.00 0.01
-6.6: 0.24 0.02 0.00 0.13 0.00 0.00 0.02
-6.4: 0.19 0.02 0.00 0.08 0.00 0.00 0.03
-6.2: 0.18 0.02 0.00 0.06 0.00 0.00 0.03
-6.0: 0.16 0.01 0.00 0.04 0.00 0.00 0.06
-5.8: 0.21 0.01 0.01 0.05 0.00 0.00 0.08
-5.6: 0.18 0.01 0.01 0.03 0.00 0.00 0.07
-5.4: 0.25 0.01 0.01 0.03 0.00 0.00 0.12
-5.2: 0.39 0.03 0.01 0.04 0.00 0.00 0.20
-5.0: 0.50 0.03 0.02 0.04 0.00 0.00 0.28
-4.8: 0.41 0.02 0.01 0.03 0.00 0.00 0.25
-4.6: 0.47 0.02 0.01 0.03 0.00 0.00 0.31
-4.4: 0.57 0.02 0.01 0.03 0.00 0.00 0.37
-4.2: 0.44 0.02 0.01 0.02 0.00 0.00 0.28
-4.0: 0.35 0.04 0.02 0.03 0.00 0.00 0.14
-3.8: 0.32 0.04 0.02 0.03 0.00 0.00 0.09
-3.6: 0.09 0.01 0.01 0.01 0.00 0.00 0.02
-3.4: 0.11 0.01 0.01 0.01 0.00 0.00 0.02
-3.2: 0.34 0.06 0.04 0.03 0.00 0.00 0.05
-3.0: 0.45 0.10 0.05 0.05 0.00 0.00 0.04
-2.8: 0.41 0.10 0.05 0.04 0.00 0.00 0.03
-2.6: 0.29 0.07 0.03 0.03 0.00 0.00 0.02
-2.4: 0.12 0.02 0.01 0.01 0.00 0.00 0.01
-2.2: 0.23 0.03 0.03 0.01 0.00 0.00 0.03
-2.0: 0.10 0.01 0.01 0.01 0.00 0.00 0.01
-1.8: 0.21 0.03 0.03 0.01 0.00 0.00 0.02
-1.6: 0.09 0.01 0.01 0.01 0.00 0.00 0.01
-1.4: 0.05 0.01 0.01 0.00 0.00 0.00 0.00
-1.2: 0.04 0.00 0.01 0.00 0.00 0.00 0.00
-1.0: 0.03 0.00 0.01 0.00 0.00 0.00 0.00
-0.8: 0.04 0.00 0.01 0.00 0.00 0.00 0.00
-0.6: 0.04 0.00 0.01 0.00 0.00 0.00 0.00
-0.4: 0.03 0.00 0.01 0.00 0.00 0.00 0.00
-0.2: 0.04 0.00 0.01 0.00 0.00 0.00 0.00
0.0: 0.04 0.00 0.01 0.00 0.00 0.00 0.00
0.8: 0.03 0.00 0.00 0.00 0.00 0.00 0.00
1.0: 0.12 0.00 0.01 0.00 0.00 0.00 0.01
1.2: 0.18 0.01 0.02 0.01 0.00 0.00 0.01
1.4: 0.09 0.00 0.01 0.00 0.00 0.00 0.00
1.6: 0.10 0.00 0.01 0.00 0.00 0.00 0.01
1.8: 0.12 0.00 0.01 0.00 0.00 0.00 0.01
2.0: 0.15 0.00 0.01 0.00 0.00 0.00 0.01
2.2: 0.15 0.00 0.01 0.00 0.00 0.01 0.01
2.4: 0.16 0.00 0.01 0.00 0.00 0.01 0.00
2.6: 0.26 0.01 0.01 0.01 0.01 0.01 0.01
2.8: 0.32 0.01 0.02 0.01 0.01 0.02 0.01
3.0: 0.33 0.01 0.02 0.01 0.01 0.02 0.01
3.2: 0.37 0.01 0.02 0.01 0.01 0.03 0.01
3.4: 0.36 0.01 0.02 0.01 0.01 0.03 0.01
3.6: 0.42 0.01 0.02 0.01 0.01 0.03 0.01
3.8: 0.40 0.01 0.02 0.01 0.01 0.03 0.01
4.0: 0.39 0.01 0.02 0.01 0.01 0.03 0.01
4.2: 0.36 0.01 0.01 0.01 0.02 0.03 0.01
4.4: 0.41 0.02 0.02 0.01 0.02 0.04 0.01
4.6: 0.46 0.02 0.02 0.01 0.02 0.05 0.01
4.8: 0.46 0.02 0.02 0.01 0.02 0.05 0.01
5.0: 0.47 0.02 0.02 0.01 0.03 0.05 0.01
5.2: 0.43 0.02 0.02 0.01 0.03 0.05 0.01
5.4: 0.41 0.02 0.02 0.01 0.03 0.04 0.01
5.6: 0.39 0.02 0.02 0.01 0.03 0.04 0.01
5.8: 0.42 0.02 0.02 0.01 0.03 0.05 0.01
6.0: 0.44 0.02 0.02 0.01 0.04 0.05 0.01
6.2: 0.47 0.02 0.02 0.01 0.04 0.06 0.01
6.4: 0.45 0.02 0.02 0.01 0.04 0.05 0.01
6.6: 0.47 0.02 0.02 0.01 0.05 0.06 0.01
6.8: 0.48 0.02 0.02 0.01 0.05 0.06 0.01
7.0: 0.50 0.02 0.03 0.01 0.06 0.06 0.01
7.2: 0.50 0.02 0.03 0.01 0.06 0.05 0.01
7.4: 0.48 0.02 0.03 0.01 0.06 0.05 0.01

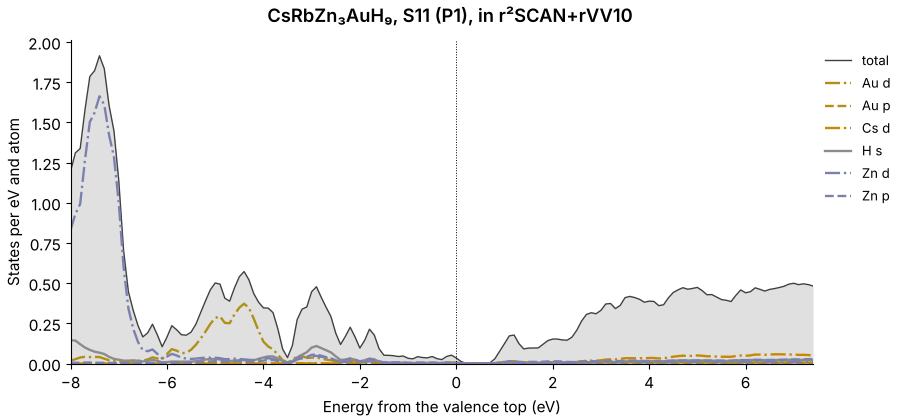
Density of states of S11, smeared by 0.1 eV. The gap on the k-mesh is 0.88 eV. The valence top has most weight on Zn p, and the conduction bottom on Au d. No bands along a path were calculated for this cell of 60 atoms.

S12, an ordered state, has 60 atoms in the cell that was calculated.
Relaxed:
P1; a 7.988, b 9.087, c 13.414, α 84.2, β 85.0, γ 74.5
Cs 0.752 0.697 0.620
Cs 0.846 0.318 0.984
Cs 0.246 0.665 0.125
Cs 0.340 0.285 0.489
Rb 0.814 0.975 0.293
Rb 0.279 0.009 0.816
Rb 0.302 0.541 0.765
Rb 0.790 0.442 0.344
Zn 0.150 0.708 0.435
Zn 0.431 0.117 0.036
Zn 0.152 0.190 0.241
Zn 0.438 0.247 0.194
Zn 0.433 0.753 0.365
Zn 0.660 0.866 0.073
Zn 0.654 0.737 0.915
Zn 0.928 0.118 0.529
Zn 0.658 0.230 0.744
Zn 0.941 0.276 0.674
Zn 0.940 0.794 0.869
Zn 0.163 0.865 0.581
H 0.846 0.818 0.122
H 0.951 0.488 0.145
H 0.614 0.001 0.473
H 0.895 0.568 0.131
H 0.080 0.012 0.058
H 0.561 0.951 0.457
H 0.993 0.674 0.384
H 0.510 0.762 0.231
H 0.347 0.596 0.383
H 0.463 0.297 0.071
H 0.228 0.352 0.232
H 0.752 0.161 0.470
H 0.628 0.687 0.039
H 0.608 0.714 0.422
H 0.011 0.971 0.053
H 0.086 0.186 0.381
H 0.573 0.273 0.266
H 0.970 0.222 0.192
H 0.532 0.032 0.650
H 0.565 0.458 0.573
H 0.197 0.416 0.978
H 0.526 0.525 0.537
H 0.480 0.981 0.635
H 0.142 0.495 0.964
H 0.520 0.711 0.843
H 0.006 0.798 0.729
H 0.865 0.631 0.878
H 0.943 0.315 0.548
H 0.744 0.387 0.726
H 0.246 0.165 0.987
H 0.149 0.668 0.562
H 0.122 0.762 0.917
H 0.340 0.823 0.640
H 0.581 0.222 0.878
H 0.097 0.310 0.726
H 0.484 0.268 0.687
Au 0.414 0.959 0.214
Au 0.181 0.990 0.397
Au 0.910 0.993 0.713
Au 0.677 0.025 0.896
Cs has 12 or 13 H at 2.91–3.57 Å (uncounted ones from 3.55); Rb has 7 or 10 H at 2.77–3.21 Å; Zn has 2 or 3 H at 1.58–1.90 Å; Au has 1 H at 1.74–1.75 Å; H–H contacts of 0.75–0.76 Å.
By those neighbours, the Cs polyhedra share corners, edges and faces with one another and form a three-dimensional network; the Rb polyhedra share corners and faces with one another and form chains; the Zn polyhedra share corners with one another and form isolated groups; no two Au share an anion. All the bonds between cations and anions together form a three-dimensional network.
Volume 15.53 Å³/atom. Energy +2.4 meV/atom above DFT's lowest, where the learned potential had +1.2 above its own lowest of these.
On the final k-mesh, 3×3×2, the largest force is 0.026 eV/Å.
The gap is 0.81 eV, and the smallest direct one 0.96 eV.
The valence top lies at k = (0.000, 0.333, 0.000) in the calculated cell's axes, and is, by the weights at the k-mesh's own edge, 38% Zn p, 32% Au p, 12% Zn s, 6% Zn d and 4% H s. Its inverse masses along x, y and z are 2.07, 0.15 and 7.59 per electron mass.
The conduction bottom lies at k = (0.333, 0.000, 0.000) in the calculated cell's axes, and is, by the weights at the k-mesh's own edge, 28% Au p, 18% Zn p, 10% H s, 10% Zn d and 8% Cs s. Its inverse masses along x, y and z are 1.30, 0.77 and 0.68 per electron mass.
The relaxation and the bands in r²SCAN+rVV10 took 9113 s on 60 CPU cores (Intel(R) Xeon(R) Processor).
In our DFT code, on that code's own k-mesh, r²SCAN without rVV10 gives a gap of 0.72 eV and the hybrid with 15.0% exact exchange 1.29 eV. That share is 1/ε∞, with ε∞ = 6.67 from r²SCAN's linear response for a separately relaxed structure of the compound. Adding the shift gives 1.39 eV.

S135, an ordered state, has 30 atoms in the cell that was calculated.
Relaxed:
P1; a 7.132, b 7.836, c 9.238, α 86.7, β 73.9, γ 87.5
Cs 0.892 0.205 0.978
Cs 0.218 0.681 0.584
Rb 0.900 0.711 0.098
Rb 0.595 0.226 0.502
Zn 0.378 0.943 0.833
Zn 0.616 0.695 0.802
Zn 0.355 0.484 0.928
Zn 0.427 0.984 0.259
Zn 0.441 0.444 0.173
Zn 0.183 0.227 0.296
H 0.878 0.409 0.649
H 0.867 0.797 0.433
H 0.939 0.052 0.617
H 0.964 0.827 0.385
H 0.952 0.358 0.593
H 0.854 0.005 0.665
H 0.552 0.857 0.682
H 0.529 0.518 0.746
H 0.167 0.948 0.805
H 0.260 0.069 0.414
H 0.265 0.406 0.351
H 0.641 0.969 0.282
H 0.466 0.159 0.827
H 0.838 0.686 0.800
H 0.150 0.493 0.887
H 0.325 0.772 0.265
H 0.959 0.226 0.304
H 0.643 0.441 0.220
Au 0.399 0.165 0.024
Au 0.397 0.762 0.071
Cs has 7 or 13 H at 2.88–3.45 Å (uncounted ones from 3.51); Rb has 7 or 12 H at 2.74–3.36 Å; Zn has 2 or 3 H at 1.57–1.83 Å; Au has 1 H at 1.73–1.75 Å; H–H contacts of 0.75 Å.
By those neighbours, the Cs polyhedra share corners and edges with one another and form chains; the Rb polyhedra share corners with one another and form chains; the Zn polyhedra share corners with one another and form isolated groups; no two Au share an anion. All the bonds between cations and anions together form a three-dimensional network.
Volume 16.50 Å³/atom. Energy +3.5 meV/atom above DFT's lowest, where the learned potential had +4.3 above its own lowest of these.
On the final k-mesh, 4×3×3, the largest force is 0.010 eV/Å.
The gap is 0.79 eV, and the smallest direct one 0.81 eV.
The valence top lies at U, off the k-mesh, whose own highest filled level is 34% Zn p, 24% Au p, 11% Zn s, 9% H s and 7% Au d. At U the inverse masses along x, y and z are 0.29, 10.91 and 0.64 per electron mass.
The conduction bottom lies at R, off the k-mesh, whose own lowest empty level is 28% Au p, 16% Zn p, 12% H s, 11% Zn d and 7% Cs d. At R the inverse masses along x, y and z are 0.19, 11.82 and 0.09 per electron mass.
The relaxation and the bands in r²SCAN+rVV10 took 116.38 CPU core-hours.
In our DFT code, on that code's own k-mesh, r²SCAN without rVV10 gives a gap of 0.82 eV and the hybrid with 15.0% exact exchange 1.43 eV. That share is 1/ε∞, with ε∞ = 6.67 from r²SCAN's linear response for a separately relaxed structure of the compound. Adding the shift gives 1.40 eV.

S1478, an ordered state, has 15 atoms in the cell that was calculated.
Relaxed:
P1; a 5.137, b 5.167, c 10.867, α 81.6, β 86.5, γ 60.5
Cs 0.091 0.640 0.130
Rb 0.427 0.062 0.739
Zn 0.747 0.471 0.525
Zn 0.421 0.921 0.345
Zn 0.093 0.799 0.526
H 0.116 0.848 0.375
H 0.420 0.129 0.440
H 0.934 0.016 0.861
H 0.932 0.603 0.597
H 0.912 0.114 0.593
H 0.716 0.545 0.374
H 0.418 0.972 0.199
H 0.601 0.660 0.972
H 0.423 0.603 0.609
Au 0.767 0.339 0.917
Cs has 8 H at 3.00–3.30 Å; Rb has 10 H at 2.88–3.23 Å; Zn has 4 H at 1.58–1.78 Å; Au has 2 H at 1.64 Å.
By those neighbours, the Cs polyhedra share corners and edges with one another and form sheets; the Rb polyhedra share corners and edges with one another and form sheets; the Zn polyhedra share corners with one another and form sheets; no two Au share an anion. All the bonds between cations and anions together form a three-dimensional network.
Volume 16.55 Å³/atom. Energy +20.8 meV/atom above DFT's lowest, where the learned potential had +26.5 above its own lowest of these.
On the final k-mesh, 5×5×2, the largest force is 0.015 eV/Å.
The gap is 3.54 eV, and the smallest direct one 3.64 eV.
The valence top lies at k = (-0.200, 0.400, 0.000) in the calculated cell's axes, and is, by the weights at the k-mesh's own edge, 50% H s, 23% Zn p and 20% Zn d. Its inverse masses along x, y and z are 1.22, 0.32 and 0.31 per electron mass.
The conduction bottom lies at Γ, and is, by the weights at the k-mesh's own edge, 65% Zn s, 21% Zn p, 6% H s and 5% H p. Its inverse masses along x, y and z are 1.52, 2.66 and 0.02 per electron mass.
The relaxation and the bands in r²SCAN+rVV10 took 4.11 CPU core-hours.
In our DFT code, on that code's own k-mesh, r²SCAN without rVV10 gives a gap of 3.57 eV and the hybrid with 15.0% exact exchange 4.69 eV. That share is 1/ε∞, with ε∞ = 6.67 from r²SCAN's linear response for a separately relaxed structure of the compound. Adding the shift gives 4.66 eV.

S148, an ordered state, has 30 atoms in the cell that was calculated.
Relaxed:
P1; a 7.145, b 7.837, c 9.185, α 87.0, β 73.9, γ 87.0
Cs 0.905 0.713 0.108
Cs 0.210 0.682 0.579
Rb 0.896 0.210 0.984
Rb 0.597 0.228 0.501
Zn 0.378 0.940 0.827
Zn 0.613 0.689 0.790
Zn 0.358 0.477 0.918
Zn 0.427 0.985 0.254
Zn 0.444 0.438 0.165
Zn 0.181 0.228 0.287
H 0.890 0.402 0.654
H 0.862 0.840 0.450
H 0.925 0.055 0.655
H 0.949 0.887 0.404
H 0.964 0.347 0.600
H 0.830 0.015 0.695
H 0.546 0.852 0.672
H 0.527 0.512 0.734
H 0.165 0.960 0.804
H 0.251 0.069 0.407
H 0.265 0.407 0.342
H 0.637 0.982 0.283
H 0.483 0.150 0.819
H 0.834 0.678 0.789
H 0.152 0.476 0.878
H 0.346 0.767 0.258
H 0.959 0.234 0.290
H 0.645 0.426 0.214
Au 0.406 0.160 0.016
Au 0.404 0.758 0.063
Cs has 7 or 12 H at 2.84–3.45 Å (uncounted ones from 3.46); Rb has 8 or 11 H at 2.77–3.34 Å (uncounted ones from 3.33); Zn has 2 or 3 H at 1.57–1.84 Å; Au has 1 H at 1.73–1.74 Å; H–H contacts of 0.75 Å.
By those neighbours, the Cs polyhedra share edges and faces with one another and form chains; the Rb polyhedra share faces with one another and form chains; the Zn polyhedra share corners with one another and form isolated groups; no two Au share an anion. All the bonds between cations and anions together form a three-dimensional network.
Volume 16.44 Å³/atom. Energy +4.0 meV/atom above DFT's lowest, where the learned potential had +4.8 above its own lowest of these.
On the final k-mesh, 4×3×3, the largest force is 0.016 eV/Å.
The gap is 0.79 eV, and the smallest direct one 0.80 eV.
The valence top lies at V, off the k-mesh, whose own highest filled level is 34% Zn p, 24% Au p, 11% Zn s, 9% H s and 7% Au d. At V the inverse masses along x, y and z are 0.28, 10.96 and 0.68 per electron mass.
The conduction bottom lies at R, off the k-mesh, whose own lowest empty level is 27% Au p, 16% Zn p, 12% H s, 11% Zn d and 7% Cs d. At R the inverse masses along x, y and z are 0.19, 12.20 and 0.21 per electron mass.
The relaxation and the bands in r²SCAN+rVV10 took 4845 s on 60 CPU cores (Intel(R) Xeon(R) Processor), not counting earlier runs of it.
In our DFT code, on that code's own k-mesh, r²SCAN without rVV10 gives a gap of 0.81 eV and the hybrid with 15.0% exact exchange 1.43 eV. That share is 1/ε∞, with ε∞ = 6.67 from r²SCAN's linear response for a separately relaxed structure of the compound. Adding the shift gives 1.40 eV.

S15, an ordered state, has 60 atoms in the cell that was calculated.
Its relaxation, from the learned potential's structure, with the volume in Å³/atom, the pressure in GPa, the largest force in eV/Å and the energy in meV/atom above the last step's:
16.297 -0.50 0.192 +8.11
15.973 -0.01 0.193 +8.53
16.195 -0.01 0.087 +6.67
16.245 +0.09 0.207 +6.55
16.301 0.00 0.638 +6.72
16.304 -0.12 0.720 +6.72
16.320 -0.15 0.572 +7.05
16.323 -0.38 0.702 +6.66
16.213 -0.39 0.348 +6.47
16.135 +0.06 0.300 +6.72
16.207 -0.04 0.281 +6.50
16.177 +0.07 0.424 +6.43
16.165 -0.39 1.634 +7.55
16.144 +0.06 0.333 +6.65
16.208 +0.02 0.215 +6.35
16.217 +0.05 0.099 +6.34
16.234 -0.09 0.098 +6.31
16.215 0.00 0.054 +6.31
16.222 +0.10 0.043 +6.30
16.273 -0.04 0.117 +6.32
16.250 -0.04 0.058 +6.29
16.250 -0.17 0.058 +6.29
15.927 +0.30 0.045 +6.69
16.214 +0.01 0.077 +6.30
16.241 +0.19 0.010 +6.28
16.282 -0.09 0.714 +6.62
16.263 -0.16 0.058 +6.29
16.263 0.00 0.035 +6.28
16.265 +0.11 0.023 +6.28
16.281 +0.03 0.031 +6.28
16.310 -0.07 0.057 +6.29
16.327 -0.11 0.016 +6.30
16.327 -0.03 0.151 +1.05
16.002 +0.22 0.164 +1.24
16.283 -0.04 0.067 +0.11
16.329 -0.19 0.140 +0.09
16.287 -0.10 0.043 +0.04
16.257 -0.07 0.059 +0.02
16.259 -0.10 0.043 +0.01
16.259 -0.15 0.161 +7.39
15.936 +0.15 0.153 +7.70
16.268 -0.11 0.049 +6.37
16.234 +0.62 0.132 +6.35
16.444 -0.21 0.603 +7.09
16.303 -0.13 0.132 +6.43
16.292 -0.79 0.230 +6.32
16.224 +0.01 0.329 +6.39
16.227 +0.09 0.112 +6.31
16.239 +0.01 0.085 +6.31
16.249 +0.08 0.078 +6.29
16.263 0.00 0.089 +6.28
16.274 -0.80 0.036 +6.27
16.259 -0.07 0.124 +6.30
16.263 -0.06 0.021 +6.28
16.263 -0.03 0.150 +1.02
15.940 +0.35 0.160 +1.35
16.235 +0.11 0.065 +0.10
16.369 -0.16 0.053 +0.08
16.369 -0.49 0.164 +7.60
16.043 -0.04 0.154 +7.70
16.248 +0.01 0.221 +6.38
16.358 -0.22 0.614 +6.73
16.481 -0.29 0.306 +6.63
16.476 -0.04 0.659 +6.56
16.489 -0.25 0.325 +6.51
16.468 -0.34 0.919 +7.01
16.484 -0.16 0.074 +6.48
16.501 -0.27 0.426 +6.49
16.441 -0.24 0.046 +6.38
16.248 +0.07 0.213 +0.98
15.925 +0.33 0.216 +1.33
16.301 -0.13 0.090 +0.09
16.221 +0.02 0.054 +0.03
16.260 -0.02 0.038 0.00
Relaxed:
P1; a 7.076, b 7.803, c 17.865, α 91.6, β 97.6, γ 93.1
Cs 0.553 0.720 0.441
Cs 0.005 0.686 0.204
Cs 0.640 0.215 0.513
Cs 0.674 0.242 0.239
Rb 0.050 0.730 0.949
Rb 0.513 0.695 0.705
Rb 0.082 0.214 0.987
Rb 0.136 0.255 0.742
Zn 0.224 0.945 0.587
Zn 0.996 0.696 0.600
Zn 0.199 0.485 0.540
Zn 0.410 0.993 0.861
Zn 0.450 0.453 0.907
Zn 0.636 0.239 0.841
Zn 0.718 0.950 0.072
Zn 0.493 0.702 0.092
Zn 0.679 0.490 0.026
Zn 0.974 0.987 0.367
Zn 0.996 0.448 0.414
Zn 0.198 0.239 0.354
H 0.762 0.405 0.668
H 0.949 0.658 0.773
H 0.778 0.022 0.718
H 0.899 0.588 0.792
H 0.718 0.343 0.693
H 0.832 0.972 0.692
H 0.127 0.855 0.661
H 0.108 0.516 0.629
H 0.451 0.952 0.600
H 0.497 0.080 0.783
H 0.521 0.419 0.815
H 0.182 0.988 0.852
H 0.134 0.160 0.586
H 0.774 0.686 0.603
H 0.425 0.498 0.565
H 0.493 0.777 0.857
H 0.857 0.246 0.836
H 0.221 0.449 0.888
H 0.258 0.352 0.148
H 0.455 0.598 0.255
H 0.352 0.951 0.264
H 0.409 0.537 0.280
H 0.207 0.282 0.167
H 0.405 0.904 0.237
H 0.631 0.862 0.150
H 0.606 0.522 0.118
H 0.946 0.966 0.085
H 0.071 0.079 0.293
H 0.088 0.418 0.326
H 0.748 0.964 0.346
H 0.623 0.163 0.076
H 0.273 0.699 0.096
H 0.908 0.491 0.046
H 0.076 0.776 0.369
H 0.421 0.246 0.354
H 0.770 0.440 0.388
Au 0.573 0.170 0.978
Au 0.556 0.773 0.955
Au 0.109 0.166 0.488
Au 0.084 0.767 0.466
Cs has 6 to 14 H at 2.87–3.51 Å; Rb has 7 to 14 H at 2.75–3.30 Å (uncounted ones from 3.33); Zn has 2 or 3 H at 1.57–1.83 Å; Au has 1 H at 1.73–1.75 Å; H–H contacts of 0.75 Å.
By those neighbours, the Cs polyhedra share corners, edges and faces with one another and form sheets; the Rb polyhedra share corners, edges and faces with one another and form sheets; the Zn polyhedra share corners with one another and form isolated groups; no two Au share an anion. All the bonds between cations and anions together form a three-dimensional network.

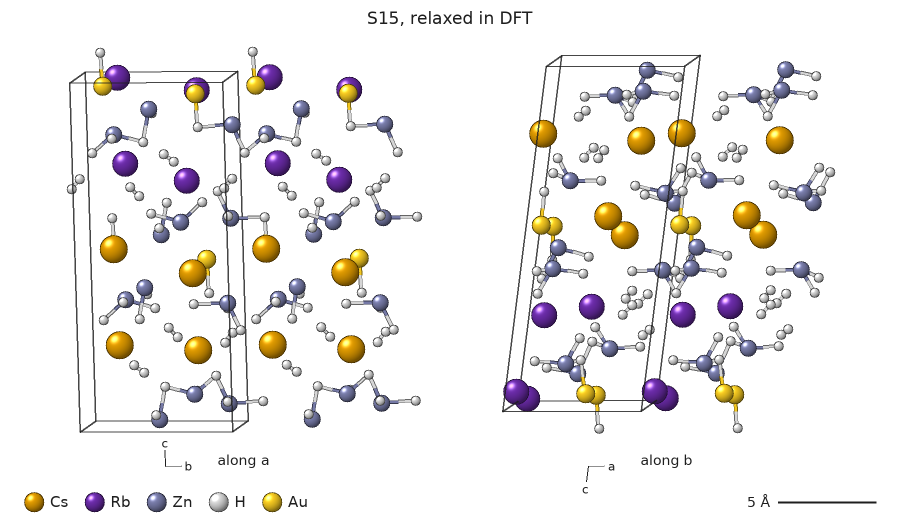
S15, relaxed in DFT, seen along a (left) and along b (right), with its conventional cell outlined. The bonds of Cs and Rb are left out.

Volume 16.26 Å³/atom. Energy 0.0 meV/atom above DFT's lowest, where the learned potential had +1.2 above its own lowest of these.
On the final k-mesh, 4×3×2, the largest force is 0.038 eV/Å.
The gap is 1.50 eV, and the smallest direct one 1.57 eV.
The valence top lies at k = (0.000, 0.333, 0.500) in the calculated cell's axes, and is, by the weights at the k-mesh's own edge, 34% Zn p, 24% Au p, 11% Zn s, 9% H s and 7% Zn d. Its inverse masses along x, y and z are 0.20, 0.40 and 0.30 per electron mass.
The conduction bottom lies at k = (0.500, 0.000, 0.500) in the calculated cell's axes, and is, by the weights at the k-mesh's own edge, 28% Au p, 15% Zn p, 13% H s, 12% Zn d and 12% Rb d. Its inverse masses along x, y and z are 1.01, 0.27 and 0.29 per electron mass.
The relaxation and the bands in r²SCAN+rVV10 took 20422 s on 60 CPU cores (Intel(R) Xeon(R) Processor), not counting earlier runs of it.
In our DFT code, on that code's own k-mesh, r²SCAN without rVV10 gives a gap of 0.82 eV and the hybrid with 17.7% exact exchange 1.55 eV. That share is 1/ε∞, with ε∞ = 5.64 from r²SCAN's linear response for this state. Adding the shift gives 2.22 eV.
The bands nearest the valence top, in eV from it:
Γ: -2.33 -2.22 -1.78 -1.73 -1.24 -1.19 -1.03 -0.99 1.88 2.15 2.42 2.62 2.77 2.87 3.03 3.06
X: -2.31 -2.23 -1.79 -1.73 -1.24 -1.21 -1.05 -0.94 1.88 2.12 2.59 2.63 2.73 2.85 2.91 3.04
Y: -2.26 -2.21 -1.67 -1.65 -1.41 -1.26 0.36 0.47 1.27 1.43 1.90 2.07 2.17 2.35 2.87 2.93
Z: -2.02 -1.90 -1.83 -1.76 -1.24 -1.20 -1.08 -0.97 1.51 1.66 2.40 2.46 2.67 2.78 3.04 3.11
R_2: -2.06 -1.98 -1.57 -1.49 -1.33 -1.28 0.28 0.43 1.26 1.39 1.54 1.74 2.16 2.25 2.67 2.82
T_2: -2.06 -1.98 -1.56 -1.50 -1.32 -1.28 0.32 0.39 1.27 1.35 1.57 1.70 2.17 2.28 2.69 2.78
U_2: -2.04 -1.89 -1.84 -1.72 -1.32 -1.11 -1.06 -1.02 1.50 1.65 2.32 2.57 2.73 2.92 3.00 3.10
V_2: -2.28 -2.22 -1.68 -1.66 -1.35 -1.29 0.40 0.43 1.28 1.38 1.89 2.08 2.22 2.30 2.93 3.06
0.2 of the way from Γ to X: -2.32 -2.22 -1.78 -1.73 -1.24 -1.19 -1.04 -0.98 1.88 2.15 2.43 2.63 2.75 2.88 3.02 3.04
0.4 of the way from Γ to X: -2.32 -2.22 -1.79 -1.73 -1.24 -1.19 -1.04 -0.97 1.88 2.14 2.46 2.65 2.73 2.90 2.99 3.02
0.6 of the way from Γ to X: -2.32 -2.23 -1.79 -1.73 -1.24 -1.20 -1.05 -0.95 1.88 2.13 2.50 2.66 2.73 2.87 2.96 3.02
0.8 of the way from Γ to X: -2.31 -2.23 -1.79 -1.73 -1.24 -1.21 -1.05 -0.94 1.88 2.13 2.55 2.64 2.74 2.84 2.93 3.04
0.2 of the way from Y to Γ: -2.27 -2.22 -1.70 -1.67 -1.40 -1.28 0.16 0.24 1.53 1.66 1.88 2.10 2.16 2.43 2.85 2.99
0.4 of the way from Y to Γ: -2.31 -2.22 -1.74 -1.69 -1.38 -1.31 -0.20 -0.14 1.86 1.95 2.09 2.16 2.23 2.57 2.89 3.07
0.6 of the way from Y to Γ: -2.33 -2.23 -1.76 -1.70 -1.36 -1.33 -0.56 -0.51 1.87 2.15 2.22 2.41 2.57 2.71 2.93 3.06
0.8 of the way from Y to Γ: -2.33 -2.23 -1.78 -1.72 -1.31 -1.28 -0.87 -0.81 1.87 2.15 2.35 2.60 2.75 2.83 2.97 3.03
0.2 of the way from Γ to Z: -2.30 -2.22 -1.79 -1.73 -1.24 -1.19 -1.04 -0.98 1.84 2.10 2.43 2.64 2.79 2.86 3.05 3.07
0.4 of the way from Γ to Z: -2.21 -2.16 -1.80 -1.74 -1.24 -1.19 -1.06 -0.98 1.74 1.98 2.42 2.68 2.75 2.91 3.04 3.14
0.6 of the way from Γ to Z: -2.15 -2.02 -1.81 -1.75 -1.24 -1.20 -1.07 -0.97 1.63 1.82 2.40 2.58 2.79 2.85 3.06 3.18
0.8 of the way from Γ to Z: -2.05 -1.93 -1.82 -1.76 -1.24 -1.20 -1.08 -0.97 1.54 1.70 2.41 2.48 2.71 2.81 3.08 3.13
0.2 of the way from R_2 to Γ: -2.08 -2.00 -1.62 -1.55 -1.32 -1.29 0.12 0.20 1.50 1.59 1.62 1.84 2.21 2.30 2.72 2.85
0.4 of the way from R_2 to Γ: -2.15 -2.04 -1.73 -1.64 -1.34 -1.30 -0.21 -0.17 1.67 1.90 2.06 2.11 2.28 2.49 2.88 2.90
0.6 of the way from R_2 to Γ: -2.23 -2.12 -1.79 -1.69 -1.35 -1.32 -0.56 -0.52 1.77 2.06 2.30 2.47 2.54 2.77 2.87 3.03
0.8 of the way from R_2 to Γ: -2.29 -2.21 -1.79 -1.72 -1.31 -1.27 -0.87 -0.82 1.84 2.13 2.37 2.61 2.77 2.86 2.94 3.07
0.2 of the way from Γ to T_2: -2.30 -2.21 -1.79 -1.71 -1.32 -1.26 -0.86 -0.83 1.85 2.13 2.36 2.60 2.78 2.86 2.95 3.06
0.4 of the way from Γ to T_2: -2.23 -2.12 -1.81 -1.67 -1.37 -1.29 -0.58 -0.51 1.77 2.05 2.28 2.43 2.53 2.81 2.92 3.02
0.6 of the way from Γ to T_2: -2.15 -2.04 -1.77 -1.60 -1.36 -1.28 -0.24 -0.14 1.68 1.90 2.02 2.09 2.22 2.61 2.81 2.96
0.8 of the way from Γ to T_2: -2.08 -2.00 -1.65 -1.53 -1.33 -1.27 0.11 0.21 1.49 1.57 1.64 1.80 2.18 2.38 2.71 2.84
0.2 of the way from U_2 to Γ: -2.07 -1.92 -1.83 -1.72 -1.31 -1.12 -1.06 -1.01 1.53 1.69 2.37 2.57 2.76 2.92 3.04 3.07
0.4 of the way from U_2 to Γ: -2.15 -2.02 -1.82 -1.72 -1.29 -1.14 -1.06 -1.01 1.61 1.80 2.46 2.57 2.79 2.91 3.05 3.15
0.6 of the way from U_2 to Γ: -2.21 -2.16 -1.80 -1.72 -1.26 -1.16 -1.05 -1.00 1.73 1.96 2.44 2.68 2.78 2.92 3.01 3.14
0.8 of the way from U_2 to Γ: -2.29 -2.22 -1.79 -1.73 -1.25 -1.18 -1.04 -0.99 1.84 2.10 2.42 2.65 2.79 2.89 3.04 3.07
0.2 of the way from Γ to V_2: -2.33 -2.23 -1.78 -1.71 -1.33 -1.26 -0.86 -0.82 1.87 2.15 2.35 2.59 2.77 2.87 2.96 3.01
0.4 of the way from Γ to V_2: -2.33 -2.23 -1.79 -1.67 -1.38 -1.31 -0.56 -0.51 1.87 2.14 2.22 2.38 2.61 2.66 2.90 3.13
0.6 of the way from Γ to V_2: -2.31 -2.23 -1.78 -1.65 -1.37 -1.31 -0.22 -0.13 1.86 1.93 2.10 2.15 2.27 2.46 2.84 3.11
0.8 of the way from Γ to V_2: -2.29 -2.22 -1.73 -1.65 -1.35 -1.30 0.15 0.25 1.51 1.64 1.88 2.13 2.19 2.34 2.86 3.10
The density of states per eV and atom, smeared by 0.1 eV, against the energy in eV from the valence top. An orbital's share counts only what lies in the atoms' spheres. Energies with no states are left out. Columns: total, H s, Zn p, Zn d, Rb d, Cs d, Au d.
-8.0: 0.57 0.10 0.01 0.24 0.00 0.00 0.03
-7.8: 1.02 0.16 0.01 0.59 0.00 0.00 0.03
-7.6: 0.77 0.16 0.01 0.43 0.00 0.00 0.01
-7.4: 1.48 0.13 0.01 1.12 0.00 0.00 0.03
-7.2: 1.88 0.12 0.01 1.53 0.00 0.00 0.04
-7.0: 1.62 0.04 0.00 1.44 0.00 0.00 0.03
-6.8: 1.74 0.02 0.00 1.57 0.00 0.00 0.03
-6.6: 1.46 0.02 0.00 1.31 0.00 0.00 0.01
-6.4: 0.51 0.01 0.00 0.44 0.00 0.00 0.01
-6.2: 0.30 0.02 0.00 0.20 0.00 0.00 0.01
-6.0: 0.18 0.01 0.00 0.09 0.00 0.00 0.02
-5.8: 0.25 0.02 0.01 0.09 0.00 0.00 0.03
-5.6: 0.08 0.01 0.00 0.02 0.00 0.00 0.02
-5.4: 0.26 0.01 0.01 0.06 0.00 0.00 0.10
-5.2: 0.13 0.01 0.00 0.03 0.00 0.00 0.04
-5.0: 0.21 0.01 0.01 0.03 0.00 0.00 0.10
-4.8: 0.36 0.03 0.01 0.04 0.00 0.00 0.17
-4.6: 0.42 0.03 0.01 0.04 0.00 0.00 0.22
-4.4: 0.55 0.03 0.02 0.04 0.00 0.00 0.33
-4.2: 0.42 0.01 0.01 0.03 0.00 0.00 0.28
-4.0: 0.56 0.02 0.01 0.03 0.00 0.00 0.37
-3.8: 0.45 0.01 0.01 0.02 0.00 0.00 0.31
-3.6: 0.34 0.03 0.01 0.03 0.00 0.00 0.17
-3.4: 0.34 0.04 0.02 0.03 0.00 0.00 0.11
-3.2: 0.22 0.03 0.02 0.02 0.00 0.00 0.06
-3.0: 0.11 0.01 0.01 0.01 0.00 0.00 0.02
-2.8: 0.25 0.03 0.03 0.02 0.00 0.00 0.05
-2.6: 0.29 0.06 0.03 0.03 0.00 0.00 0.03
-2.4: 0.53 0.12 0.06 0.06 0.00 0.00 0.04
-2.2: 0.38 0.09 0.04 0.04 0.00 0.00 0.03
-2.0: 0.14 0.03 0.02 0.01 0.00 0.00 0.01
-1.8: 0.17 0.03 0.02 0.01 0.00 0.00 0.02
-1.6: 0.16 0.02 0.02 0.01 0.00 0.00 0.02
-1.4: 0.17 0.02 0.02 0.01 0.00 0.00 0.02
-1.2: 0.18 0.02 0.03 0.01 0.00 0.00 0.01
-1.0: 0.09 0.01 0.02 0.00 0.00 0.00 0.00
-0.8: 0.01 0.00 0.00 0.00 0.00 0.00 0.00
-0.2: 0.08 0.00 0.01 0.00 0.00 0.00 0.00
0.0: 0.13 0.01 0.02 0.00 0.00 0.00 0.01
0.2: 0.01 0.00 0.00 0.00 0.00 0.00 0.00
1.4: 0.02 0.00 0.00 0.00 0.00 0.00 0.00
1.6: 0.11 0.00 0.01 0.00 0.00 0.00 0.00
1.8: 0.24 0.01 0.03 0.01 0.00 0.00 0.01
2.0: 0.15 0.00 0.02 0.00 0.00 0.00 0.01
2.2: 0.12 0.00 0.01 0.00 0.00 0.00 0.00
2.4: 0.14 0.00 0.01 0.00 0.00 0.00 0.00
2.6: 0.14 0.00 0.01 0.00 0.00 0.01 0.00
2.8: 0.19 0.01 0.01 0.00 0.00 0.01 0.01
3.0: 0.24 0.01 0.01 0.01 0.01 0.01 0.01
3.2: 0.27 0.01 0.01 0.01 0.01 0.01 0.01
3.4: 0.28 0.01 0.01 0.01 0.01 0.02 0.01
3.6: 0.32 0.01 0.01 0.01 0.01 0.02 0.01
3.8: 0.42 0.01 0.02 0.01 0.01 0.03 0.01
4.0: 0.38 0.01 0.02 0.01 0.01 0.02 0.01
4.2: 0.38 0.01 0.02 0.01 0.01 0.03 0.01
4.4: 0.38 0.01 0.02 0.01 0.01 0.03 0.01
4.6: 0.42 0.02 0.02 0.01 0.02 0.04 0.01
4.8: 0.47 0.02 0.02 0.01 0.02 0.04 0.01
5.0: 0.47 0.02 0.02 0.01 0.02 0.04 0.01
5.2: 0.43 0.02 0.02 0.01 0.02 0.04 0.01
5.4: 0.47 0.02 0.02 0.01 0.03 0.04 0.01
5.6: 0.46 0.02 0.02 0.01 0.03 0.05 0.01
5.8: 0.46 0.02 0.02 0.01 0.03 0.05 0.01
6.0: 0.44 0.02 0.02 0.01 0.03 0.05 0.01
6.2: 0.45 0.02 0.02 0.01 0.04 0.05 0.01
6.4: 0.43 0.02 0.02 0.01 0.04 0.05 0.01
6.6: 0.44 0.02 0.02 0.01 0.04 0.05 0.01
6.8: 0.46 0.02 0.02 0.01 0.04 0.06 0.01
7.0: 0.46 0.02 0.02 0.01 0.05 0.06 0.01
7.2: 0.49 0.02 0.02 0.01 0.06 0.05 0.01
7.4: 0.48 0.02 0.02 0.01 0.06 0.05 0.01
7.6: 0.48 0.02 0.03 0.01 0.06 0.05 0.01
7.8: 0.46 0.02 0.02 0.01 0.06 0.05 0.01
8.0: 0.47 0.02 0.03 0.01 0.06 0.05 0.01
8.2: 0.47 0.02 0.03 0.01 0.06 0.04 0.01
8.4: 0.42 0.02 0.03 0.01 0.06 0.04 0.01
8.6: 0.45 0.02 0.03 0.01 0.06 0.04 0.01
8.8: 0.43 0.02 0.03 0.01 0.06 0.03 0.01
9.0: 0.46 0.02 0.03 0.01 0.06 0.03 0.01
9.2: 0.46 0.02 0.03 0.01 0.06 0.03 0.01
9.4: 0.42 0.02 0.03 0.01 0.05 0.03 0.01
9.6: 0.45 0.02 0.03 0.01 0.05 0.03 0.01
9.8: 0.46 0.02 0.04 0.01 0.05 0.03 0.01
10.0: 0.39 0.02 0.03 0.01 0.04 0.02 0.00
10.2: 0.45 0.02 0.03 0.01 0.04 0.03 0.01
10.4: 0.43 0.02 0.03 0.01 0.04 0.02 0.00
10.6: 0.49 0.02 0.03 0.01 0.05 0.03 0.00
10.8: 0.45 0.02 0.03 0.01 0.04 0.03 0.00
11.0: 0.49 0.02 0.03 0.01 0.04 0.03 0.00
11.2: 0.42 0.01 0.03 0.01 0.04 0.02 0.00
11.4: 0.44 0.02 0.03 0.01 0.03 0.02 0.00
11.6: 0.45 0.01 0.03 0.01 0.03 0.02 0.00
11.8: 0.42 0.01 0.03 0.01 0.03 0.02 0.00

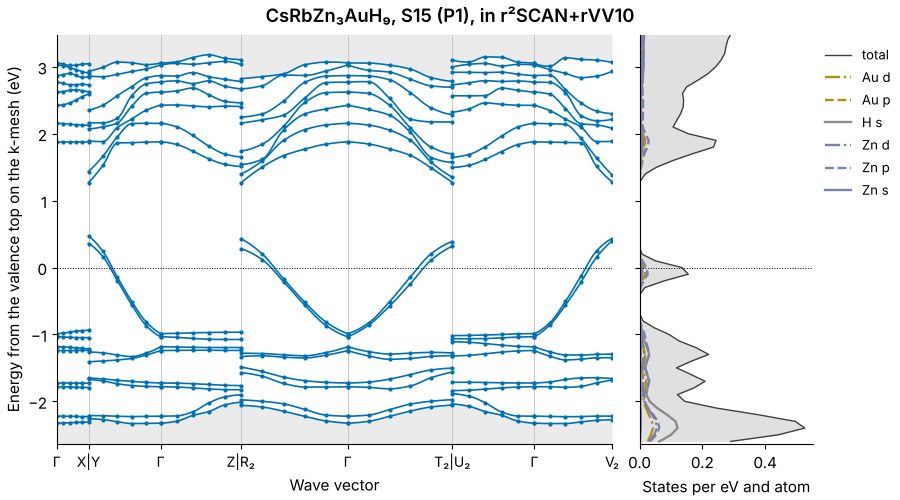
Bands and density of states of S15, in its cell of 60 atoms. The gap is 1.50 eV on the k-mesh, which misses an edge, and 0.79 eV along this path. On the mesh the valence top has most weight on Zn p, and the conduction bottom on Au p. Dots are calculated levels and lines join them in order of energy; only 16 bands round the valence top were kept, and any others lie in the grey areas.

S16, an ordered state of polymorph S7, has 60 atoms in the cell that was calculated.
Relaxed:
P1; a 8.072, b 10.595, c 11.895, α 75.1, β 83.1, γ 75.8
Cs 0.498 0.335 0.384
Cs 0.569 0.497 0.972
Cs 0.011 0.812 0.881
Cs 0.041 0.054 0.443
Rb 0.290 0.797 0.201
Rb 0.119 0.257 0.049
Rb 0.807 0.284 0.701
Rb 0.637 0.738 0.590
Zn 0.023 0.556 0.703
Zn 0.986 0.445 0.418
Zn 0.761 0.617 0.165
Zn 0.071 0.527 0.202
Zn 0.331 0.462 0.733
Zn 0.608 0.130 0.978
Zn 0.505 0.076 0.190
Zn 0.502 0.950 0.916
Zn 0.269 0.104 0.670
Zn 0.582 0.022 0.699
Zn 0.805 0.967 0.244
Zn 0.090 0.619 0.484
H 0.113 0.037 0.950
H 0.805 0.324 0.196
H 0.404 0.763 0.810
H 0.790 0.257 0.194
H 0.019 0.063 0.965
H 0.383 0.711 0.785
H 0.854 0.525 0.779
H 0.378 0.336 0.872
H 0.171 0.576 0.788
H 0.112 0.376 0.300
H 0.930 0.509 0.108
H 0.347 0.873 0.954
H 0.493 0.220 0.085
H 0.502 0.515 0.692
H 0.765 0.205 0.941
H 0.700 0.748 0.030
H 0.232 0.571 0.126
H 0.599 0.552 0.203
H 0.435 0.884 0.391
H 0.252 0.839 0.625
H 0.613 0.585 0.423
H 0.231 0.784 0.604
H 0.391 0.829 0.422
H 0.520 0.599 0.445
H 0.317 0.060 0.238
H 0.849 0.837 0.381
H 0.634 0.081 0.294
H 0.629 0.876 0.801
H 0.437 0.996 0.614
H 0.839 0.360 0.452
H 0.988 0.701 0.598
H 0.971 0.029 0.206
H 0.251 0.684 0.438
H 0.204 0.234 0.535
H 0.738 0.068 0.619
H 0.105 0.042 0.709
Au 0.403 0.205 0.803
Au 0.684 0.876 0.101
Au 0.886 0.707 0.310
Au 0.185 0.365 0.602
Cs has 9 to 13 H at 2.92–3.54 Å (uncounted ones from 3.60); Rb has 6 to 14 H at 2.77–3.21 Å; Zn has 2 or 3 H at 1.58–1.86 Å; Au has 1 H at 1.74–1.75 Å; H–H contacts of 0.75–0.76 Å.
By those neighbours, the Cs polyhedra share corners, edges and faces with one another and form sheets; the Rb polyhedra share edges with one another and form isolated groups; the Zn polyhedra share corners with one another and form isolated groups; no two Au share an anion. All the bonds between cations and anions together form a three-dimensional network.
Volume 15.85 Å³/atom. Energy +1.8 meV/atom above DFT's lowest, where the learned potential had +1.3 above its own lowest of these.
On the final k-mesh, 3×3×2, the largest force is 0.037 eV/Å.
The gap is 0.91 eV, and direct.
The valence top lies at k = (0.000, 0.000, 0.000) in the calculated cell's axes, and is, by the weights at the k-mesh's own edge, 38% Zn p, 33% Au p, 10% Zn s, 6% Zn d and 4% H s. Its inverse masses along x, y and z are 1.81, 3.45 and 5.58 per electron mass.
The conduction bottom lies at k = (0.000, 0.000, 0.000) in the calculated cell's axes, and is, by the weights at the k-mesh's own edge, 31% Au d, 24% Zn p, 20% Zn s, 6% Au p and 4% Zn d. Its inverse masses along x, y and z are 2.04, 3.19 and 6.87 per electron mass.
The relaxation and the bands in r²SCAN+rVV10 took 12030 s on 60 CPU cores (Intel(R) Xeon(R) Processor).
In our DFT code, on that code's own k-mesh, r²SCAN without rVV10 gives a gap of 0.77 eV and the hybrid with 15.0% exact exchange 1.34 eV. That share is 1/ε∞, with ε∞ = 6.67 from r²SCAN's linear response for a separately relaxed structure of the compound. Adding the shift gives 1.49 eV.

S19, an ordered state, has 60 atoms in the cell that was calculated.
Relaxed:
P1; a 8.075, b 9.134, c 13.347, α 83.6, β 85.9, γ 74.8
Cs 0.847 0.320 0.970
Cs 0.246 0.680 0.123
Cs 0.794 0.483 0.323
Cs 0.369 0.280 0.473
Rb 0.815 0.004 0.282
Rb 0.274 0.009 0.809
Rb 0.736 0.693 0.633
Rb 0.284 0.543 0.757
Zn 0.138 0.728 0.427
Zn 0.429 0.118 0.030
Zn 0.155 0.201 0.232
Zn 0.436 0.258 0.183
Zn 0.424 0.776 0.374
Zn 0.655 0.871 0.074
Zn 0.646 0.741 0.916
Zn 0.928 0.139 0.524
Zn 0.647 0.233 0.738
Zn 0.932 0.282 0.677
Zn 0.927 0.799 0.864
Zn 0.143 0.877 0.577
H 0.068 0.018 0.053
H 0.974 0.496 0.114
H 0.706 0.975 0.486
H 0.916 0.573 0.100
H 0.001 0.977 0.048
H 0.660 0.920 0.470
H 0.999 0.705 0.356
H 0.504 0.775 0.240
H 0.340 0.617 0.389
H 0.462 0.299 0.059
H 0.230 0.364 0.218
H 0.758 0.194 0.460
H 0.623 0.692 0.041
H 0.592 0.738 0.438
H 0.838 0.821 0.126
H 0.089 0.206 0.370
H 0.569 0.291 0.254
H 0.978 0.230 0.178
H 0.532 0.017 0.643
H 0.548 0.476 0.579
H 0.203 0.418 0.969
H 0.508 0.545 0.543
H 0.476 0.971 0.627
H 0.149 0.498 0.956
H 0.512 0.711 0.844
H 0.978 0.804 0.723
H 0.852 0.636 0.878
H 0.955 0.327 0.551
H 0.731 0.391 0.721
H 0.245 0.161 0.980
H 0.111 0.690 0.553
H 0.111 0.768 0.911
H 0.315 0.822 0.641
H 0.574 0.222 0.873
H 0.073 0.313 0.744
H 0.473 0.269 0.680
Au 0.415 0.970 0.214
Au 0.175 0.011 0.394
Au 0.896 0.001 0.707
Au 0.670 0.026 0.892
Cs has 10 to 13 H at 2.93–3.57 Å (uncounted ones from 3.60); Rb has 7 to 12 H at 2.77–3.29 Å (uncounted ones from 3.37); Zn has 2 or 3 H at 1.59–1.89 Å; Au has 1 H at 1.74–1.75 Å; H–H contacts of 0.75–0.76 Å.
By those neighbours, the Cs polyhedra share corners, edges and faces with one another and form sheets; the Rb polyhedra share corners, edges and faces with one another and form sheets; the Zn polyhedra share corners with one another and form isolated groups; no two Au share an anion. All the bonds between cations and anions together form a three-dimensional network.
Volume 15.73 Å³/atom. Energy +2.8 meV/atom above DFT's lowest, where the learned potential had +1.5 above its own lowest of these.
On the final k-mesh, 3×3×2, the largest force is 0.036 eV/Å.
The gap is 0.80 eV, and the smallest direct one 0.93 eV.
The valence top lies at k = (0.000, 0.333, 0.000) in the calculated cell's axes, and is, by the weights at the k-mesh's own edge, 37% Zn p, 32% Au p, 12% Zn s, 6% Zn d and 4% H s. Its inverse masses along x, y and z are 2.26, 0.19 and 7.69 per electron mass.
The conduction bottom lies at k = (0.333, 0.000, 0.000) in the calculated cell's axes, and is, by the weights at the k-mesh's own edge, 27% Au p, 18% Zn p, 10% H s, 10% Zn d and 7% Cs s. Its inverse masses along x, y and z are 1.22, 0.81 and 0.64 per electron mass.
The relaxation and the bands in r²SCAN+rVV10 took 122.2 CPU core-hours.
In our DFT code, on that code's own k-mesh, r²SCAN without rVV10 gives a gap of 0.68 eV and the hybrid with 15.0% exact exchange 1.26 eV. That share is 1/ε∞, with ε∞ = 6.67 from r²SCAN's linear response for a separately relaxed structure of the compound. Adding the shift gives 1.37 eV.

S20, an ordered state, has 60 atoms in the cell that was calculated.
Relaxed:
P1; a 8.106, b 9.127, c 13.306, α 84.0, β 86.9, γ 75.5
Cs 0.272 0.522 0.769
Cs 0.832 0.316 0.976
Cs 0.240 0.691 0.128
Cs 0.796 0.484 0.339
Rb 0.806 0.006 0.293
Rb 0.273 0.011 0.802
Rb 0.690 0.699 0.656
Rb 0.367 0.302 0.459
Zn 0.153 0.729 0.422
Zn 0.421 0.123 0.029
Zn 0.155 0.207 0.235
Zn 0.432 0.267 0.181
Zn 0.434 0.788 0.376
Zn 0.650 0.883 0.077
Zn 0.636 0.741 0.925
Zn 0.931 0.133 0.526
Zn 0.635 0.215 0.727
Zn 0.918 0.274 0.681
Zn 0.915 0.800 0.869
Zn 0.145 0.873 0.578
H 0.070 0.023 0.052
H 0.952 0.505 0.129
H 0.826 0.887 0.506
H 0.895 0.583 0.115
H 0.999 0.984 0.055
H 0.769 0.848 0.481
H 0.024 0.704 0.344
H 0.512 0.789 0.242
H 0.357 0.624 0.388
H 0.453 0.307 0.056
H 0.230 0.371 0.219
H 0.758 0.185 0.462
H 0.617 0.700 0.050
H 0.598 0.757 0.443
H 0.833 0.840 0.127
H 0.099 0.211 0.375
H 0.568 0.300 0.252
H 0.974 0.234 0.186
H 0.535 0.025 0.571
H 0.552 0.469 0.570
H 0.175 0.425 0.992
H 0.509 0.537 0.536
H 0.479 0.981 0.550
H 0.116 0.502 0.978
H 0.499 0.707 0.855
H 0.968 0.793 0.728
H 0.839 0.636 0.886
H 0.958 0.318 0.557
H 0.711 0.379 0.712
H 0.239 0.166 0.977
H 0.120 0.686 0.547
H 0.096 0.776 0.917
H 0.315 0.818 0.645
H 0.563 0.219 0.863
H 0.043 0.305 0.760
H 0.465 0.242 0.666
Au 0.413 0.981 0.216
Au 0.179 0.016 0.398
Au 0.893 0.989 0.706
Au 0.657 0.026 0.890
Cs has 12 or 13 H at 2.99–3.59 Å (uncounted ones from 3.65); Rb has 6 to 11 H at 2.71–3.39 Å (uncounted ones from 3.30); Zn has 2 or 3 H at 1.59–1.90 Å (uncounted ones from 1.91); Au has 1 H at 1.73–1.75 Å; H–H contacts of 0.75–0.76 Å.
By those neighbours, the Cs polyhedra share corners, edges and faces with one another and form a three-dimensional network; the Rb polyhedra share corners and edges with one another and form chains; the Zn polyhedra share corners with one another and form isolated groups; no two Au share an anion. All the bonds between cations and anions together form a three-dimensional network.
Volume 15.79 Å³/atom. Energy +2.7 meV/atom above DFT's lowest, where the learned potential had +1.6 above its own lowest of these.
On the final k-mesh, 3×3×2, the largest force is 0.040 eV/Å.
The gap is 0.87 eV, and the smallest direct one 0.96 eV.
The valence top lies at k = (0.000, 0.333, 0.000) in the calculated cell's axes, and is, by the weights at the k-mesh's own edge, 37% Zn p, 32% Au p, 12% Zn s, 6% Zn d and 4% H s. Its inverse masses along x, y and z are 1.91, 0.19 and 7.04 per electron mass.
The conduction bottom lies at k = (0.333, 0.000, 0.000) in the calculated cell's axes, and is, by the weights at the k-mesh's own edge, 27% Au p, 18% Zn p, 10% H s, 10% Zn d and 8% Rb s. Its inverse masses along x, y and z are 1.14, 0.78 and 0.65 per electron mass.
The relaxation and the bands in r²SCAN+rVV10 took 5310 s on 60 CPU cores (AMD EPYC), not counting earlier runs of it.
In our DFT code, on that code's own k-mesh, r²SCAN without rVV10 gives a gap of 0.70 eV and the hybrid with 15.0% exact exchange 1.28 eV. That share is 1/ε∞, with ε∞ = 6.67 from r²SCAN's linear response for a separately relaxed structure of the compound. Adding the shift gives 1.45 eV.

S200, an ordered state, has 60 atoms in the cell that was calculated.
Relaxed:
P1; a 7.414, b 8.861, c 15.722, α 87.6, β 79.9, γ 78.7
Cs 0.287 0.631 0.862
Cs 0.690 0.281 0.629
Cs 0.261 0.634 0.343
Cs 0.715 0.278 0.148
Rb 0.102 0.789 0.613
Rb 0.875 0.123 0.877
Rb 0.105 0.808 0.109
Rb 0.871 0.104 0.382
Zn 0.259 0.139 0.998
Zn 0.385 0.215 0.848
Zn 0.322 0.011 0.758
Zn 0.736 0.784 0.989
Zn 0.656 0.901 0.732
Zn 0.591 0.697 0.642
Zn 0.241 0.129 0.501
Zn 0.382 0.216 0.357
Zn 0.326 0.023 0.257
Zn 0.718 0.773 0.492
Zn 0.650 0.889 0.234
Zn 0.595 0.696 0.134
H 0.102 0.407 0.649
H 0.962 0.444 0.835
H 0.548 0.392 0.972
H 0.876 0.505 0.842
H 0.015 0.467 0.656
H 0.429 0.519 0.519
H 0.239 0.307 0.939
H 0.238 0.212 0.777
H 0.040 0.085 0.528
H 0.737 0.605 0.552
H 0.739 0.700 0.713
H 0.937 0.827 0.963
H 0.331 0.159 0.597
H 0.546 0.312 0.818
H 0.148 0.928 0.770
H 0.647 0.753 0.894
H 0.431 0.600 0.672
H 0.830 0.984 0.721
H 0.122 0.430 0.150
H 0.946 0.425 0.332
H 0.382 0.458 0.507
H 0.855 0.482 0.339
H 0.031 0.486 0.157
H 0.595 0.454 0.984
H 0.216 0.300 0.443
H 0.254 0.224 0.276
H 0.053 0.103 0.027
H 0.761 0.612 0.047
H 0.722 0.688 0.215
H 0.924 0.809 0.464
H 0.353 0.168 0.093
H 0.544 0.315 0.338
H 0.144 0.951 0.261
H 0.623 0.744 0.397
H 0.433 0.597 0.153
H 0.832 0.961 0.230
Au 0.475 0.975 0.592
Au 0.502 0.937 0.898
Au 0.488 0.981 0.091
Au 0.489 0.931 0.399
Cs has 10 H at 2.98–3.55 Å; Rb has 6 or 8 H at 2.71–3.25 Å; Zn has 2 or 3 H at 1.59–1.80 Å; Au has 1 H at 1.76 Å; H–H contacts of 0.75 Å.
By those neighbours, the Cs polyhedra share edges with one another and form chains; the Rb polyhedra share edges with one another and form chains; the Zn polyhedra share corners with one another and form isolated groups; no two Au share an anion. All the bonds between cations and anions together form a three-dimensional network.
Volume 16.62 Å³/atom. Energy +8.3 meV/atom above DFT's lowest, where the learned potential had +7.5 above its own lowest of these.
On the final k-mesh, 3×3×2, the largest force is 0.019 eV/Å.
The gap is 0.76 eV, and the smallest direct one 0.80 eV.
The valence top lies at k = (0.333, 0.000, 0.000) in the calculated cell's axes, and is, by the weights at the k-mesh's own edge, 38% Zn p, 32% Au p, 11% Zn s, 7% Zn d and 3% H s. Its inverse masses along x, y and z are 0.50, 0.04 and 8.49 per electron mass.
The conduction bottom lies at k = (0.000, 0.000, 0.000) in the calculated cell's axes, and is, by the weights at the k-mesh's own edge, 25% Zn p, 21% Au d, 15% Au p, 11% Zn s and 5% Zn d. Its inverse masses along x, y and z are 0.76, 0.10 and 7.44 per electron mass.
The relaxation and the bands in r²SCAN+rVV10 took 1569 s on 60 CPU cores (Intel(R) Xeon(R) Processor), not counting earlier runs of it.
In our DFT code, on that code's own k-mesh, r²SCAN without rVV10 gives a gap of 0.78 eV and the hybrid with 15.0% exact exchange 1.40 eV. That share is 1/ε∞, with ε∞ = 6.67 from r²SCAN's linear response for a separately relaxed structure of the compound. Adding the shift gives 1.38 eV.

S201, an ordered state, has 60 atoms in the cell that was calculated.
Relaxed:
P1; a 8.938, b 9.831, c 11.684, α 93.8, β 98.5, γ 96.5
Cs 0.374 0.780 0.497
Cs 0.714 0.217 0.481
Cs 0.368 0.287 0.979
Cs 0.719 0.709 0.000
Rb 0.205 0.941 0.163
Rb 0.882 0.056 0.816
Rb 0.191 0.441 0.661
Rb 0.896 0.557 0.317
Zn 0.865 0.630 0.628
Zn 0.789 0.842 0.540
Zn 0.992 0.901 0.419
Zn 0.219 0.875 0.855
Zn 0.096 0.095 0.560
Zn 0.299 0.155 0.438
Zn 0.869 0.121 0.124
Zn 0.785 0.335 0.046
Zn 0.981 0.404 0.919
Zn 0.222 0.367 0.351
Zn 0.107 0.593 0.059
Zn 0.303 0.661 0.932
H 0.580 0.901 0.215
H 0.567 0.149 0.798
H 0.601 0.794 0.739
H 0.507 0.097 0.763
H 0.521 0.849 0.179
H 0.486 0.203 0.240
H 0.698 0.679 0.558
H 0.794 0.837 0.395
H 0.909 0.991 0.050
H 0.390 0.319 0.420
H 0.294 0.160 0.584
H 0.179 0.006 0.929
H 0.837 0.074 0.265
H 0.691 0.951 0.590
H 0.077 0.806 0.342
H 0.251 0.923 0.714
H 0.397 0.046 0.389
H 0.010 0.191 0.637
H 0.573 0.420 0.699
H 0.568 0.633 0.317
H 0.549 0.194 0.204
H 0.511 0.580 0.279
H 0.515 0.367 0.662
H 0.539 0.805 0.774
H 0.700 0.168 0.052
H 0.781 0.349 0.901
H 0.902 0.499 0.552
H 0.388 0.829 0.927
H 0.306 0.648 0.078
H 0.185 0.498 0.426
H 0.835 0.583 0.769
H 0.687 0.437 0.106
H 0.058 0.308 0.837
H 0.253 0.414 0.209
H 0.400 0.559 0.872
H 0.030 0.690 0.142
Au 0.022 0.147 0.331
Au 0.066 0.850 0.647
Au 0.021 0.651 0.835
Au 0.066 0.346 0.144
Cs has 9 or 10 H at 2.98–3.56 Å (uncounted ones from 3.58); Rb has 7 H at 2.75–3.25 Å; Zn has 2 or 3 H at 1.59–1.80 Å; Au has 1 H at 1.76–1.77 Å; H–H contacts of 0.75 Å.
By those neighbours, the Cs polyhedra share edges with one another and form chains; the Rb polyhedra share edges with one another and form chains; the Zn polyhedra share corners with one another and form isolated groups; no two Au share an anion. All the bonds between cations and anions together form isolated groups and a three-dimensional network.
Volume 16.76 Å³/atom. Energy +8.1 meV/atom above DFT's lowest, where the learned potential had +7.5 above its own lowest of these.
On the final k-mesh, 3×3×2, the largest force is 0.035 eV/Å.
The gap is 0.76 eV, and direct.
The valence top lies at k = (0.000, 0.000, 0.000) in the calculated cell's axes, and is, by the weights at the k-mesh's own edge, 38% Zn p, 33% Au p, 11% Zn s, 7% Zn d and 4% H s. Its inverse masses along x, y and z are 0.09, 4.23 and 5.20 per electron mass.
The conduction bottom lies at k = (0.000, 0.000, 0.000) in the calculated cell's axes, and is, by the weights at the k-mesh's own edge, 29% Zn p, 24% Au d, 13% Zn s, 11% Au p and 6% H s. Its inverse masses along x, y and z are 0.48, 4.88 and 5.04 per electron mass.
The relaxation and the bands in r²SCAN+rVV10 took 214.13 CPU core-hours.
In our DFT code, on that code's own k-mesh, r²SCAN without rVV10 gives a gap of 0.72 eV and the hybrid with 15.0% exact exchange 1.25 eV. That share is 1/ε∞, with ε∞ = 6.67 from r²SCAN's linear response for a separately relaxed structure of the compound. Adding the shift gives 1.30 eV.

S204, an ordered state, has 30 atoms in the cell that was calculated.
Relaxed:
P1; a 7.421, b 7.858, c 8.915, α 87.4, β 78.7, γ 80.0
Cs 0.730 0.297 0.368
Cs 0.294 0.721 0.719
Rb 0.895 0.779 0.200
Rb 0.128 0.239 0.887
Zn 0.750 0.000 0.866
Zn 0.619 0.296 0.784
Zn 0.677 0.484 0.984
Zn 0.274 0.018 0.222
Zn 0.347 0.535 0.103
Zn 0.404 0.723 0.303
H 0.881 0.708 0.578
H 0.052 0.333 0.569
H 0.535 0.020 0.576
H 0.141 0.319 0.512
H 0.970 0.689 0.519
H 0.492 0.997 0.512
H 0.773 0.117 0.696
H 0.758 0.446 0.784
H 0.954 0.943 0.905
H 0.251 0.901 0.391
H 0.265 0.573 0.303
H 0.070 0.076 0.182
H 0.655 0.813 0.837
H 0.457 0.345 0.688
H 0.855 0.470 0.061
H 0.370 0.206 0.251
H 0.566 0.672 0.400
H 0.169 0.548 0.027
Au 0.516 0.817 0.022
Au 0.508 0.202 0.065
Cs has 10 H at 2.99–3.56 Å; Rb has 7 H at 2.75–3.22 Å; Zn has 2 or 3 H at 1.59–1.79 Å; Au has 1 H at 1.76 Å; H–H contacts of 0.75 Å.
By those neighbours, the Cs polyhedra share edges with one another and form chains; the Rb polyhedra share edges with one another and form chains; the Zn polyhedra share corners with one another and form isolated groups; no two Au share an anion. All the bonds between cations and anions together form a three-dimensional network.
Volume 16.73 Å³/atom. Energy +6.7 meV/atom above DFT's lowest, where the learned potential had +7.7 above its own lowest of these.
On the final k-mesh, 3×3×3, the largest force is 0.028 eV/Å.
The gap is 0.65 eV, and the smallest direct one 0.71 eV.
The valence top lies at T, off the k-mesh, whose own highest filled level is 34% Zn p, 24% Au p, 11% Zn s, 10% H s and 8% Zn d. At T the inverse masses along x, y and z are 0.77, 9.05 and 0.05 per electron mass.
The conduction bottom lies at Y, off the k-mesh, whose own lowest empty level is 27% Au p, 20% Zn p, 8% Zn d, 7% Cs s and 7% H s. At Y the inverse masses along x, y and z are 0.88, 8.30 and 0.12 per electron mass.
The relaxation and the bands in r²SCAN+rVV10 took 63.5 CPU core-hours.
In our DFT code, on that code's own k-mesh, r²SCAN without rVV10 gives a gap of 0.70 eV and the hybrid with 15.0% exact exchange 1.32 eV. That share is 1/ε∞, with ε∞ = 6.67 from r²SCAN's linear response for a separately relaxed structure of the compound. Adding the shift gives 1.27 eV.

S225, an ordered state, has 30 atoms in the cell that was calculated.
Relaxed:
P1; a 7.243, b 7.724, c 9.807, α 105.5, β 109.0, γ 95.9
Cs 0.048 0.814 0.233
Cs 0.004 0.207 0.910
Rb 0.982 0.579 0.623
Rb 0.379 0.475 0.437
Zn 0.472 0.124 0.178
Zn 0.743 0.392 0.236
Zn 0.491 0.556 0.108
Zn 0.457 0.898 0.739
Zn 0.485 0.480 0.842
Zn 0.724 0.729 0.830
H 0.097 0.201 0.485
H 0.472 0.102 0.532
H 0.856 0.935 0.541
H 0.484 0.098 0.458
H 0.020 0.198 0.411
H 0.967 0.955 0.565
H 0.976 0.421 0.273
H 0.679 0.602 0.291
H 0.267 0.144 0.203
H 0.258 0.808 0.589
H 0.270 0.399 0.706
H 0.647 0.813 0.677
H 0.516 0.897 0.182
H 0.667 0.278 0.346
H 0.285 0.539 0.139
H 0.512 0.143 0.767
H 0.960 0.797 0.909
H 0.658 0.494 0.748
Au 0.528 0.835 0.001
Au 0.535 0.208 0.957
Cs has 7 or 11 H at 2.94–3.50 Å (uncounted ones from 3.58); Rb has 6 or 12 H at 2.65–3.18 Å (uncounted ones from 3.18); Zn has 2 or 3 H at 1.59–1.82 Å; Au has 1 H at 1.74 Å; H–H contacts of 0.75 Å.
By those neighbours, the Cs polyhedra share corners and edges with one another and form sheets; the Rb polyhedra share edges with one another and form chains; the Zn polyhedra share corners with one another and form isolated groups; no two Au share an anion. All the bonds between cations and anions together form a three-dimensional network.
Volume 16.30 Å³/atom. Energy +9.8 meV/atom above DFT's lowest, where the learned potential had +9.4 above its own lowest of these.
On the final k-mesh, 4×3×3, the largest force is 0.008 eV/Å.
The gap is 0.86 eV, and the smallest direct one 0.91 eV.
The valence top lies at X, off the k-mesh, whose own highest filled level is 33% Zn p, 24% Au p, 13% Zn s, 9% H s and 8% Au d. At X the inverse masses along x, y and z are 0.37, 9.31 and 0.12 per electron mass.
The conduction bottom lies at Γ, and is, by the weights at the k-mesh's own edge, 25% Zn p, 24% Au p, 9% H s, 8% Zn d and 5% Au d. Its inverse masses along x, y and z are 0.82, 0.36 and 0.46 per electron mass.
The relaxation and the bands in r²SCAN+rVV10 took 188.58 CPU core-hours.
In our DFT code, on that code's own k-mesh, r²SCAN without rVV10 gives a gap of 1.32 eV and the hybrid with 15.0% exact exchange 1.93 eV. That share is 1/ε∞, with ε∞ = 6.67 from r²SCAN's linear response for a separately relaxed structure of the compound. Adding the shift gives 1.48 eV.

S26, an ordered state of polymorph S15, has 60 atoms in the cell that was calculated.
The relaxation didn't finish. Its last structure:
P1; a 7.079, b 7.776, c 17.957, α 91.7, β 97.9, γ 92.9
Cs 0.145 0.261 0.739
Cs 0.539 0.724 0.436
Cs 0.023 0.687 0.203
Cs 0.631 0.222 0.506
Rb 0.066 0.731 0.952
Rb 0.502 0.702 0.703
Rb 0.102 0.216 0.989
Rb 0.669 0.245 0.239
Zn 0.215 0.951 0.580
Zn 0.983 0.706 0.595
Zn 0.185 0.494 0.535
Zn 0.432 0.991 0.865
Zn 0.470 0.456 0.911
Zn 0.654 0.241 0.846
Zn 0.736 0.955 0.077
Zn 0.514 0.705 0.096
Zn 0.699 0.491 0.030
Zn 0.956 0.996 0.362
Zn 0.986 0.453 0.407
Zn 0.187 0.241 0.347
H 0.737 0.404 0.665
H 0.940 0.662 0.774
H 0.777 0.012 0.724
H 0.887 0.592 0.792
H 0.701 0.342 0.692
H 0.828 0.963 0.696
H 0.119 0.864 0.655
H 0.094 0.524 0.622
H 0.443 0.960 0.596
H 0.517 0.080 0.788
H 0.539 0.422 0.820
H 0.203 0.979 0.855
H 0.123 0.165 0.579
H 0.762 0.700 0.599
H 0.412 0.506 0.562
H 0.528 0.779 0.862
H 0.875 0.247 0.842
H 0.240 0.456 0.892
H 0.280 0.353 0.149
H 0.469 0.603 0.251
H 0.343 0.981 0.247
H 0.428 0.541 0.276
H 0.231 0.282 0.168
H 0.398 0.930 0.222
H 0.650 0.866 0.154
H 0.629 0.525 0.122
H 0.965 0.967 0.087
H 0.052 0.082 0.287
H 0.077 0.422 0.320
H 0.729 0.987 0.346
H 0.640 0.167 0.080
H 0.293 0.699 0.099
H 0.928 0.491 0.049
H 0.049 0.782 0.363
H 0.409 0.246 0.343
H 0.759 0.441 0.380
Au 0.591 0.172 0.982
Au 0.577 0.775 0.960
Au 0.103 0.174 0.481
Au 0.068 0.773 0.461
Cs has 7 or 12 H at 2.84–3.53 Å (uncounted ones from 3.42); Rb has 7 or 14 H at 2.79–3.27 Å; Zn has 2 or 3 H at 1.57–1.82 Å; Au has 1 H at 1.74–1.75 Å; H–H contacts of 0.75–0.76 Å.
By those neighbours, the Cs polyhedra share edges with one another and form chains; the Rb polyhedra share edges with one another and form chains; the Zn polyhedra share corners with one another and form isolated groups; no two Au share an anion. All the bonds between cations and anions together form a three-dimensional network.
Volume 16.29 Å³/atom. Energy +8.4 meV/atom above DFT's lowest, where the learned potential had +1.8 above its own lowest of these.
On the final k-mesh, 2×2×1, the largest force is 0.198 eV/Å.
The gap is 0.77 eV, and direct.
The valence top lies at k = (0.000, 0.500, 0.000) in the calculated cell's axes, and is, by the weights at the k-mesh's own edge, 39% Zn p, 34% Au p, 10% Zn s, 6% Zn d and 4% H s. Its inverse masses along x, y and z are 0.41, 11.64 and 0.60 per electron mass.
The conduction bottom lies at k = (0.000, 0.500, 0.000) in the calculated cell's axes, and is, by the weights at the k-mesh's own edge, 32% Au d, 28% Zn p, 16% Zn s, 6% Au p and 4% H s. Its inverse masses along x, y and z are 0.04, 12.46 and 0.43 per electron mass.
The relaxation and the bands in r²SCAN+rVV10 took 1368 s on 60 CPU cores (AMD EPYC), not counting earlier runs of it.
In our DFT code, on that code's own k-mesh, r²SCAN without rVV10 gives a gap of 0.79 eV and the hybrid with 15.0% exact exchange 1.40 eV. That share is 1/ε∞, with ε∞ = 6.67 from r²SCAN's linear response for a separately relaxed structure of the compound. Adding the shift gives 1.39 eV.

S315, an ordered state, has 15 atoms in the cell that was calculated.
Relaxed:
P1; a 5.082, b 5.483, c 8.350, α 91.7, β 91.4, γ 90.5
Cs 0.323 0.747 0.934
Rb 0.801 0.727 0.452
Zn 0.807 0.264 0.778
Zn 0.298 0.238 0.588
Zn 0.855 0.289 0.132
H 0.231 0.278 0.089
H 0.813 0.550 0.768
H 0.679 0.132 0.262
H 0.294 0.011 0.436
H 0.053 0.107 0.689
H 0.303 0.519 0.555
H 0.815 0.577 0.127
H 0.553 0.108 0.687
H 0.804 0.127 0.954
Au 0.315 0.169 0.263
Cs has 11 H at 2.95–3.38 Å; Rb has 9 H at 2.81–3.13 Å; Zn has 3 or 4 H at 1.57–1.75 Å; Au has 3 H at 1.64–1.86 Å.
By those neighbours, the Cs polyhedra share corners and faces with one another and form sheets; the Rb polyhedra share edges with one another and form chains; the Zn polyhedra share corners with one another and form chains; no two Au share an anion. All the bonds between cations and anions together form a three-dimensional network.
Volume 15.50 Å³/atom. Energy +2.0 meV/atom above DFT's lowest, where the learned potential had +12.4 above its own lowest of these.
On the final k-mesh, 5×4×3, the largest force is 0.015 eV/Å.
The gap is 2.10 eV, and the smallest direct one 2.35 eV.
The valence top lies at X, and is, by the weights at the k-mesh's own edge, 42% Au d, 23% H s, 14% Zn p, 10% Au p and 6% Zn d. Its inverse masses along x, y and z are 4.86, 0.07 and 0.63 per electron mass.
The conduction bottom lies at R_2, off the k-mesh, whose own lowest empty level is 27% Au p, 18% Zn p, 11% Cs s, 9% Rb d and 7% Cs d. At R_2 the inverse masses along x, y and z are 0.47, 1.85 and 1.84 per electron mass.
The relaxation and the bands in r²SCAN+rVV10 took 4.89 CPU core-hours.
In our DFT code, on that code's own k-mesh, r²SCAN without rVV10 gives a gap of 2.25 eV and the hybrid with 15.0% exact exchange 3.09 eV. That share is 1/ε∞, with ε∞ = 6.67 from r²SCAN's linear response for a separately relaxed structure of the compound. Adding the shift gives 2.94 eV.

S32, an ordered state, has 60 atoms in the cell that was calculated.
The relaxation didn't finish. Its last structure:
P1; a 8.140, b 10.642, c 11.729, α 73.2, β 84.4, γ 78.2
Cs 0.107 0.261 0.032
Cs 0.587 0.775 0.539
Cs 0.504 0.322 0.381
Cs 0.043 0.061 0.443
Rb 0.288 0.800 0.192
Rb 0.831 0.264 0.714
Rb 0.576 0.493 0.964
Rb 0.006 0.802 0.874
Zn 0.995 0.558 0.704
Zn 0.997 0.450 0.412
Zn 0.771 0.619 0.149
Zn 0.077 0.530 0.189
Zn 0.301 0.482 0.746
Zn 0.607 0.140 0.987
Zn 0.528 0.054 0.208
Zn 0.505 0.968 0.913
Zn 0.264 0.122 0.671
Zn 0.573 0.044 0.691
Zn 0.832 0.963 0.241
Zn 0.089 0.636 0.484
H 0.069 0.022 0.940
H 0.819 0.320 0.215
H 0.380 0.764 0.848
H 0.806 0.253 0.210
H 0.983 0.033 0.971
H 0.370 0.715 0.815
H 0.967 0.706 0.600
H 0.390 0.345 0.874
H 0.126 0.565 0.809
H 0.117 0.380 0.293
H 0.934 0.521 0.089
H 0.338 0.904 0.949
H 0.490 0.206 0.106
H 0.445 0.568 0.715
H 0.758 0.225 0.959
H 0.705 0.762 0.017
H 0.235 0.578 0.109
H 0.614 0.545 0.183
H 0.553 0.623 0.350
H 0.225 0.851 0.649
H 0.646 0.461 0.538
H 0.203 0.797 0.629
H 0.473 0.630 0.388
H 0.572 0.469 0.581
H 0.368 0.008 0.285
H 0.891 0.822 0.376
H 0.676 0.064 0.303
H 0.619 0.898 0.797
H 0.419 0.025 0.605
H 0.852 0.361 0.449
H 0.830 0.509 0.770
H 0.996 0.027 0.201
H 0.238 0.721 0.448
H 0.195 0.258 0.531
H 0.722 0.091 0.602
H 0.107 0.048 0.715
Au 0.411 0.223 0.799
Au 0.695 0.879 0.097
Au 0.901 0.704 0.296
Au 0.184 0.382 0.603
Cs has 9 to 14 H at 2.90–3.63 Å (uncounted ones from 3.49); Rb has 7 to 10 H at 2.77–3.24 Å; Zn has 2 or 3 H at 1.58–1.89 Å; Au has 1 H at 1.74–1.75 Å; H–H contacts of 0.75 Å.
By those neighbours, the Cs polyhedra share corners, edges and faces with one another and form sheets; the Rb polyhedra share corners and edges with one another and form chains; the Zn polyhedra share corners with one another and form isolated groups; no two Au share an anion. All the bonds between cations and anions together form a three-dimensional network.
Volume 15.86 Å³/atom. Energy +3.0 meV/atom above DFT's lowest, where the learned potential had +1.9 above its own lowest of these.
On the final k-mesh, 3×3×2, the largest force is 0.067 eV/Å.
The gap is 0.77 eV, and the smallest direct one 0.83 eV.
The valence top lies at k = (0.000, 0.000, 0.000) in the calculated cell's axes, and is, by the weights at the k-mesh's own edge, 37% Zn p, 32% Au p, 12% Zn s, 6% Zn d and 4% H s. Its inverse masses along x, y and z are 2.60, 3.37 and 6.17 per electron mass.
The conduction bottom lies at k = (0.333, 0.000, 0.000) in the calculated cell's axes, and is, by the weights at the k-mesh's own edge, 27% Au p, 18% Zn p, 10% H s, 10% Zn d and 6% Cs s. Its inverse masses along x, y and z are 1.25, 1.07 and 0.60 per electron mass.
The relaxation and the bands in r²SCAN+rVV10 took 17960 s on 60 CPU cores (Intel(R) Xeon(R) Processor), not counting earlier runs of it.
In our DFT code, on that code's own k-mesh, r²SCAN without rVV10 gives a gap of 0.67 eV and the hybrid with 17.7% exact exchange 1.35 eV. That share is 1/ε∞, with ε∞ = 5.64 from r²SCAN's linear response for S15, since this one's own ε∞ wasn't calculated. Adding the shift gives 1.44 eV.

S33, an ordered state of polymorph S36, has 30 atoms in the cell that was calculated.
Relaxed:
P1; a 7.041, b 7.835, c 9.376, α 87.0, β 74.3, γ 87.3
Cs 0.209 0.681 0.588
Cs 0.589 0.245 0.515
Rb 0.900 0.205 0.012
Rb 0.899 0.719 0.091
Zn 0.364 0.944 0.843
Zn 0.605 0.695 0.807
Zn 0.348 0.480 0.934
Zn 0.436 0.980 0.260
Zn 0.450 0.443 0.170
Zn 0.193 0.228 0.297
H 0.900 0.366 0.696
H 0.826 0.637 0.448
H 0.942 0.999 0.545
H 0.896 0.568 0.409
H 0.970 0.298 0.656
H 0.865 0.955 0.605
H 0.531 0.855 0.692
H 0.518 0.516 0.755
H 0.147 0.959 0.820
H 0.269 0.068 0.412
H 0.279 0.407 0.349
H 0.653 0.965 0.284
H 0.467 0.154 0.837
H 0.831 0.690 0.800
H 0.140 0.481 0.895
H 0.333 0.769 0.266
H 0.968 0.232 0.304
H 0.659 0.443 0.209
Au 0.405 0.162 0.029
Au 0.394 0.762 0.074
Cs has 13 H at 2.86–3.38 Å (uncounted ones from 3.45); Rb has 7 H at 2.80–3.28 Å; Zn has 2 or 3 H at 1.57–1.83 Å; Au has 1 H at 1.74 Å; H–H contacts of 0.75 Å.
By those neighbours, the Cs polyhedra share edges with one another and form sheets; the Rb polyhedra share edges with one another and form chains; the Zn polyhedra share corners with one another and form isolated groups; no two Au share an anion. All the bonds between cations and anions together form a three-dimensional network.
Volume 16.56 Å³/atom. Energy +1.8 meV/atom above DFT's lowest, where the learned potential had +1.9 above its own lowest of these.
On the final k-mesh, 4×3×3, the largest force is 0.031 eV/Å.
The gap is 0.76 eV, and the smallest direct one 0.79 eV.
The valence top lies at V, off the k-mesh, whose own highest filled level is 34% Zn p, 24% Au p, 11% Zn s, 9% H s and 8% Au d. At V the inverse masses along x, y and z are 0.39, 11.38 and 0.59 per electron mass.
The conduction bottom lies at R, off the k-mesh, whose own lowest empty level is 29% Au p, 17% Zn p, 12% H s, 12% Rb s and 11% Zn d. At R the inverse masses along x, y and z are 0.21, 12.20 and 0.10 per electron mass.
The relaxation and the bands in r²SCAN+rVV10 took 63.38 CPU core-hours.
In our DFT code, on that code's own k-mesh, r²SCAN without rVV10 gives a gap of 0.79 eV and the hybrid with 15.0% exact exchange 1.41 eV. That share is 1/ε∞, with ε∞ = 6.67 from r²SCAN's linear response for a separately relaxed structure of the compound. Adding the shift gives 1.38 eV.

S34, an ordered state, has 30 atoms in the cell that was calculated.
Its relaxation, from the learned potential's structure, with the volume in Å³/atom, the pressure in GPa, the largest force in eV/Å and the energy in meV/atom above the last step's:
16.524 -0.43 0.197 +8.42
16.196 -0.16 0.197 +8.74
16.435 +0.01 0.225 +6.94
16.456 +0.05 0.328 +7.00
16.532 -0.02 0.127 +6.80
16.511 -0.06 0.314 +6.59
16.462 -0.07 0.168 +6.58
16.465 -0.05 0.082 +6.46
16.478 -0.07 0.059 +6.45
16.469 -0.08 0.023 +6.43
16.469 +0.02 0.153 +1.04
16.141 +0.30 0.166 +1.36
16.490 -0.04 0.074 +0.14
16.523 -0.10 0.066 +0.10
16.519 -0.09 0.068 +0.04
16.477 -0.02 0.030 0.00
Relaxed:
P1; a 7.029, b 7.819, c 9.357, α 86.9, β 74.4, γ 87.3
Cs 0.209 0.689 0.598
Cs 0.591 0.255 0.526
Rb 0.901 0.214 0.023
Rb 0.900 0.730 0.100
Zn 0.363 0.954 0.853
Zn 0.605 0.706 0.816
Zn 0.349 0.490 0.944
Zn 0.438 0.990 0.270
Zn 0.451 0.453 0.179
Zn 0.195 0.238 0.307
H 0.902 0.368 0.707
H 0.829 0.645 0.456
H 0.940 0.996 0.535
H 0.896 0.575 0.417
H 0.972 0.301 0.667
H 0.862 0.951 0.593
H 0.530 0.866 0.701
H 0.519 0.526 0.764
H 0.145 0.968 0.829
H 0.271 0.078 0.422
H 0.282 0.417 0.359
H 0.656 0.976 0.294
H 0.464 0.166 0.847
H 0.832 0.702 0.809
H 0.139 0.491 0.905
H 0.336 0.778 0.277
H 0.969 0.242 0.315
H 0.661 0.452 0.218
Au 0.405 0.172 0.039
Au 0.395 0.772 0.084
Cs has 13 H at 2.85–3.37 Å; Rb has 7 H at 2.80–3.27 Å; Zn has 2 or 3 H at 1.57–1.83 Å; Au has 1 H at 1.74 Å; H–H contacts of 0.75 Å.
By those neighbours, the Cs polyhedra share edges with one another and form sheets; the Rb polyhedra share edges with one another and form chains; the Zn polyhedra share corners with one another and form isolated groups; no two Au share an anion. All the bonds between cations and anions together form a three-dimensional network.

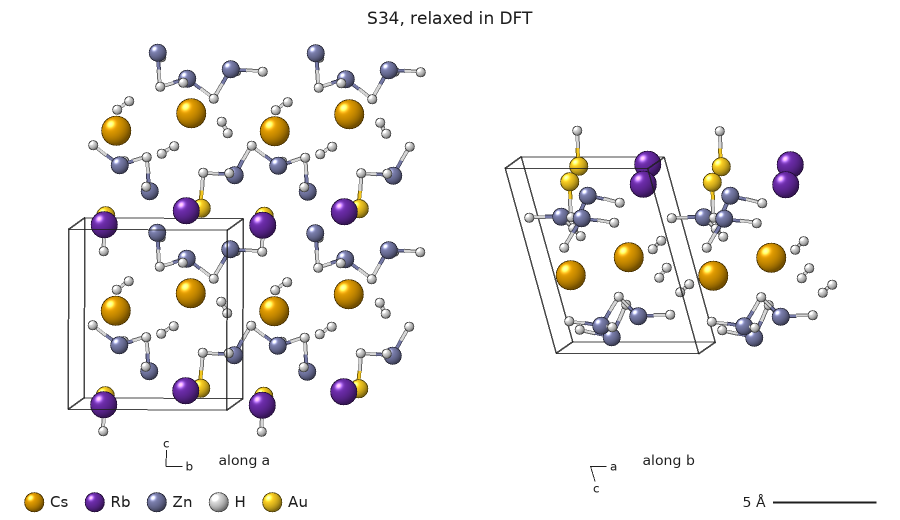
S34, relaxed in DFT, seen along a (left) and along b (right), with its conventional cell outlined. The bonds of Cs and Rb are left out.

Volume 16.48 Å³/atom. Energy +1.8 meV/atom above DFT's lowest, where the learned potential had +1.9 above its own lowest of these.
On the final k-mesh, 4×3×3, the largest force is 0.030 eV/Å.
The gap is 0.77 eV, and the smallest direct one 0.80 eV.
The valence top lies at V, off the k-mesh, whose own highest filled level is 34% Zn p, 24% Au p, 11% Zn s, 9% H s and 8% Au d. At V the inverse masses along x, y and z are 0.40, 11.30 and 0.59 per electron mass.
The conduction bottom lies at R, off the k-mesh, whose own lowest empty level is 29% Au p, 17% Zn p, 12% H s, 12% Rb s and 11% Zn d. At R the inverse masses along x, y and z are 0.20, 12.07 and 0.09 per electron mass.
The relaxation and the bands in r²SCAN+rVV10 took 3462 s on 60 CPU cores (Intel(R) Xeon(R) Processor).
In our DFT code, on that code's own k-mesh, r²SCAN without rVV10 gives a gap of 0.80 eV and the hybrid with 15.0% exact exchange 1.42 eV. That share is 1/ε∞, with ε∞ = 6.67 from r²SCAN's linear response for a separately relaxed structure of the compound. Adding the shift gives 1.39 eV.
The bands nearest the valence top, in eV from it:
Γ: -2.90 -2.51 -2.48 -2.42 -2.27 -1.74 -1.18 -0.96 1.94 2.84 2.95 3.11 3.24 3.31 3.32 3.53
X: -2.81 -2.54 -2.44 -2.38 -2.31 -1.72 -1.22 -1.04 1.99 2.32 2.60 2.95 3.19 3.45 3.73 3.73
Y: -2.79 -2.52 -2.48 -2.34 -2.30 -1.63 -1.38 0.38 1.37 1.97 2.34 2.89 2.91 3.71 3.75 3.84
Z: -2.89 -2.54 -2.39 -2.20 -1.94 -1.78 -1.08 -1.01 1.63 2.29 2.85 2.93 3.11 3.69 3.87 3.98
R: -2.82 -2.56 -2.49 -2.08 -2.07 -1.54 -1.27 0.43 1.26 1.74 2.33 2.77 2.80 3.59 3.80 3.96
T: -2.79 -2.53 -2.50 -2.10 -2.06 -1.47 -1.31 0.29 1.35 1.58 2.12 2.80 3.36 3.37 3.74 3.76
U: -2.84 -2.48 -2.38 -2.25 -2.02 -1.72 -1.29 -1.08 1.58 2.54 2.82 3.14 3.15 3.79 3.89 3.93
V: -2.79 -2.54 -2.45 -2.43 -2.36 -1.59 -1.27 0.49 1.29 1.96 2.04 3.33 3.41 3.54 3.61 3.85
0.5 of the way from Γ to X: -2.86 -2.52 -2.45 -2.40 -2.29 -1.73 -1.21 -0.98 1.95 2.61 2.78 2.85 3.18 3.32 3.61 3.83
0.5 of the way from Y to Γ: -2.76 -2.52 -2.47 -2.39 -2.30 -1.71 -1.34 -0.35 1.90 2.36 2.62 2.95 3.10 3.52 3.60 3.76
0.5 of the way from Γ to Z: -2.91 -2.47 -2.37 -2.31 -2.16 -1.76 -1.13 -0.99 1.77 2.54 2.89 3.05 3.28 3.47 3.61 3.75
0.5 of the way from R to Γ: -2.84 -2.50 -2.37 -2.30 -2.15 -1.78 -1.28 -0.41 1.85 2.28 2.71 2.82 3.33 3.50 3.57 3.64
0.5 of the way from Γ to T: -2.86 -2.45 -2.44 -2.29 -2.13 -1.73 -1.29 -0.36 1.77 2.27 2.57 2.90 3.27 3.49 3.51 3.83
0.5 of the way from U to Γ: -2.87 -2.48 -2.35 -2.33 -2.17 -1.75 -1.24 -1.00 1.77 2.65 2.95 3.05 3.30 3.46 3.56 3.71
0.5 of the way from Γ to V: -2.77 -2.53 -2.44 -2.42 -2.32 -1.75 -1.28 -0.38 1.97 2.30 2.34 2.83 3.46 3.49 3.62 3.87
The density of states per eV and atom, smeared by 0.1 eV, against the energy in eV from the valence top. An orbital's share counts only what lies in the atoms' spheres. Energies with no states are left out. Columns: total, H s, Zn p, Zn d, Rb d, Cs d, Au d.
-8.0: 0.52 0.08 0.01 0.21 0.00 0.00 0.03
-7.8: 1.17 0.23 0.01 0.59 0.00 0.00 0.03
-7.6: 0.76 0.16 0.01 0.41 0.00 0.00 0.01
-7.4: 1.45 0.09 0.01 1.16 0.00 0.00 0.03
-7.2: 1.92 0.13 0.01 1.54 0.00 0.00 0.04
-7.0: 1.62 0.05 0.00 1.43 0.00 0.00 0.03
-6.8: 1.72 0.02 0.00 1.56 0.00 0.00 0.03
-6.6: 1.51 0.02 0.00 1.35 0.00 0.00 0.02
-6.4: 0.50 0.01 0.00 0.43 0.00 0.00 0.01
-6.2: 0.31 0.02 0.00 0.21 0.00 0.00 0.02
-6.0: 0.16 0.01 0.00 0.08 0.00 0.00 0.02
-5.8: 0.26 0.02 0.01 0.09 0.00 0.00 0.04
-5.6: 0.08 0.01 0.00 0.03 0.00 0.00 0.02
-5.4: 0.27 0.01 0.01 0.07 0.00 0.00 0.10
-5.2: 0.13 0.01 0.00 0.02 0.00 0.00 0.04
-5.0: 0.22 0.01 0.01 0.03 0.00 0.00 0.10
-4.8: 0.34 0.02 0.01 0.04 0.00 0.00 0.15
-4.6: 0.43 0.03 0.01 0.04 0.00 0.00 0.21
-4.4: 0.56 0.03 0.02 0.04 0.00 0.00 0.34
-4.2: 0.44 0.01 0.01 0.03 0.00 0.00 0.29
-4.0: 0.60 0.02 0.02 0.03 0.00 0.00 0.40
-3.8: 0.42 0.01 0.01 0.02 0.00 0.00 0.29
-3.6: 0.31 0.03 0.01 0.02 0.00 0.00 0.15
-3.4: 0.35 0.04 0.02 0.03 0.00 0.00 0.11
-3.2: 0.22 0.03 0.01 0.02 0.00 0.00 0.06
-3.0: 0.11 0.01 0.01 0.01 0.00 0.00 0.03
-2.8: 0.25 0.03 0.03 0.02 0.00 0.00 0.05
-2.6: 0.29 0.06 0.03 0.03 0.00 0.00 0.03
-2.4: 0.58 0.13 0.07 0.06 0.00 0.00 0.05
-2.2: 0.36 0.08 0.04 0.04 0.00 0.00 0.03
-2.0: 0.11 0.03 0.01 0.01 0.00 0.00 0.01
-1.8: 0.14 0.02 0.02 0.01 0.00 0.00 0.01
-1.6: 0.19 0.03 0.03 0.01 0.00 0.00 0.02
-1.4: 0.15 0.02 0.02 0.01 0.00 0.00 0.01
-1.2: 0.19 0.03 0.03 0.01 0.00 0.00 0.01
-1.0: 0.11 0.01 0.02 0.01 0.00 0.00 0.00
-0.8: 0.01 0.00 0.00 0.00 0.00 0.00 0.00
-0.2: 0.07 0.00 0.01 0.00 0.00 0.00 0.00
0.0: 0.14 0.01 0.02 0.01 0.00 0.00 0.01
0.2: 0.01 0.00 0.00 0.00 0.00 0.00 0.00
1.4: 0.01 0.00 0.00 0.00 0.00 0.00 0.00
1.6: 0.11 0.00 0.01 0.00 0.00 0.00 0.00
1.8: 0.27 0.01 0.03 0.01 0.00 0.00 0.01
2.0: 0.17 0.00 0.02 0.00 0.00 0.00 0.01
2.2: 0.09 0.00 0.01 0.00 0.00 0.00 0.00
2.4: 0.15 0.00 0.01 0.00 0.00 0.00 0.00
2.6: 0.11 0.00 0.01 0.00 0.00 0.00 0.00
2.8: 0.20 0.01 0.01 0.01 0.00 0.01 0.01
3.0: 0.25 0.01 0.01 0.01 0.01 0.01 0.01
3.2: 0.24 0.01 0.01 0.01 0.01 0.01 0.01
3.4: 0.28 0.01 0.01 0.01 0.01 0.01 0.01
3.6: 0.35 0.01 0.01 0.01 0.01 0.02 0.01
3.8: 0.44 0.01 0.02 0.01 0.01 0.03 0.01
4.0: 0.41 0.01 0.02 0.01 0.01 0.03 0.01
4.2: 0.36 0.01 0.02 0.01 0.01 0.03 0.01
4.4: 0.39 0.01 0.02 0.01 0.01 0.03 0.01
4.6: 0.43 0.02 0.02 0.01 0.01 0.04 0.01
4.8: 0.40 0.02 0.02 0.01 0.01 0.04 0.01
5.0: 0.49 0.02 0.02 0.01 0.02 0.04 0.01
5.2: 0.46 0.02 0.02 0.01 0.03 0.04 0.01
5.4: 0.48 0.02 0.02 0.01 0.03 0.05 0.01
5.6: 0.41 0.02 0.02 0.01 0.03 0.04 0.01
5.8: 0.44 0.02 0.02 0.01 0.03 0.05 0.01
6.0: 0.48 0.02 0.02 0.01 0.04 0.05 0.01
6.2: 0.46 0.02 0.02 0.01 0.04 0.05 0.01
6.4: 0.48 0.02 0.02 0.01 0.04 0.06 0.01
6.6: 0.44 0.02 0.02 0.01 0.04 0.05 0.01
6.8: 0.44 0.02 0.02 0.01 0.04 0.05 0.01
7.0: 0.53 0.02 0.03 0.01 0.05 0.06 0.01
7.2: 0.49 0.02 0.02 0.01 0.05 0.06 0.01
7.4: 0.44 0.02 0.02 0.01 0.05 0.05 0.01
7.6: 0.49 0.02 0.03 0.01 0.06 0.05 0.01
7.8: 0.45 0.02 0.02 0.01 0.05 0.05 0.01

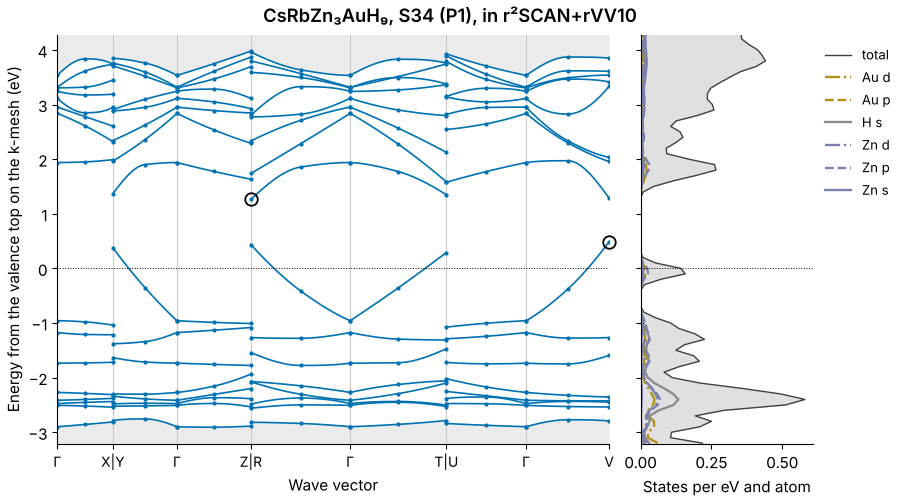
Bands and density of states of S34, in its cell of 30 atoms. The gap is 0.77 eV and indirect. The valence top lies at V and the conduction bottom at R. On the k-mesh, which misses both, the highest filled level has most weight on Zn p, and the lowest empty one on Au p. Dots are calculated levels and lines join them in order of energy; only 16 bands round the valence top were kept, and any others lie in the grey areas. Rings mark the band edges.

S36, an ordered state, has 60 atoms in the cell that was calculated.
Its relaxation, from the learned potential's structure, with the volume in Å³/atom, the pressure in GPa, the largest force in eV/Å and the energy in meV/atom above the last step's:
16.218 -0.34 0.181 +1.60
16.544 -0.66 0.182 +1.94
16.174 -0.15 0.152 +0.38
16.136 +0.02 0.630 +0.63
16.126 -0.05 0.507 +0.55
16.073 +0.08 0.605 +0.29
16.072 +0.04 0.835 +0.50
16.098 -0.12 0.487 +0.54
16.135 -0.11 0.443 +0.23
16.166 -0.13 0.700 +0.53
16.135 -0.01 0.443 +0.24
16.459 -0.39 0.441 +0.51
16.201 -0.15 0.920 +0.46
16.258 -0.15 0.460 +0.38
16.238 -0.14 0.412 +0.32
16.187 -0.02 0.947 +0.55
16.157 +0.05 0.130 +0.22
16.177 -0.08 0.474 +0.21
16.119 -0.12 1.856 +1.57
16.133 -0.16 0.088 +0.19
16.082 +0.03 0.103 +0.07
16.099 +0.01 0.083 +0.05
16.121 -0.04 0.071 +0.03
16.104 0.00 0.074 +0.03
16.114 +0.06 0.049 +0.02
16.210 -0.10 0.231 +0.07
16.152 +0.33 0.051 +0.01
16.152 -0.07 0.052 0.00
15.831 +0.26 0.064 +0.38
16.142 -0.03 0.040 0.00
Relaxed:
P1; a 10.075, b 10.238, c 10.802, α 95.6, β 108.5, γ 109.7
Cs 0.116 0.156 0.869
Cs 0.977 0.326 0.538
Cs 0.120 0.648 0.378
Cs 0.587 0.552 0.234
Rb 0.590 0.049 0.732
Rb 0.514 0.433 0.679
Rb 0.005 0.845 0.053
Rb 0.512 0.929 0.173
Zn 0.835 0.119 0.062
Zn 0.799 0.349 0.056
Zn 0.921 0.402 0.885
Zn 0.268 0.854 0.841
Zn 0.180 0.087 0.530
Zn 0.303 0.125 0.359
Zn 0.830 0.643 0.584
Zn 0.808 0.874 0.546
Zn 0.931 0.899 0.374
Zn 0.270 0.356 0.346
Zn 0.172 0.587 0.037
Zn 0.289 0.618 0.859
H 0.686 0.616 0.968
H 0.485 0.341 0.946
H 0.541 0.229 0.239
H 0.435 0.381 0.924
H 0.645 0.665 0.952
H 0.599 0.245 0.206
H 0.681 0.168 0.024
H 0.743 0.384 0.901
H 0.812 0.997 0.944
H 0.422 0.303 0.380
H 0.358 0.102 0.519
H 0.301 0.979 0.960
H 0.829 0.598 0.744
H 0.796 0.448 0.175
H 0.869 0.274 0.759
H 0.273 0.916 0.689
H 0.298 0.504 0.757
H 0.228 0.219 0.650
H 0.662 0.101 0.477
H 0.483 0.835 0.451
H 0.506 0.733 0.711
H 0.435 0.877 0.429
H 0.615 0.144 0.453
H 0.558 0.742 0.674
H 0.684 0.703 0.538
H 0.751 0.880 0.381
H 0.792 0.505 0.475
H 0.415 0.794 0.879
H 0.346 0.601 0.021
H 0.301 0.476 0.469
H 0.832 0.052 0.212
H 0.803 0.999 0.639
H 0.891 0.767 0.256
H 0.269 0.431 0.200
H 0.311 0.015 0.251
H 0.221 0.722 0.155
Au 0.030 0.129 0.288
Au 0.075 0.858 0.620
Au 0.024 0.635 0.801
Au 0.072 0.353 0.122
Cs has 6 to 13 H at 2.86–3.46 Å (uncounted ones from 3.51); Rb has 7 to 14 H at 2.78–3.34 Å; Zn has 2 or 3 H at 1.57–1.84 Å; Au has 1 H at 1.74–1.75 Å; H–H contacts of 0.75 Å.
By those neighbours, the Cs polyhedra share corners and edges with one another and form chains; the Rb polyhedra share corners, edges and faces with one another and form a three-dimensional network; the Zn polyhedra share corners with one another and form isolated groups; no two Au share an anion. All the bonds between cations and anions together form a three-dimensional network.

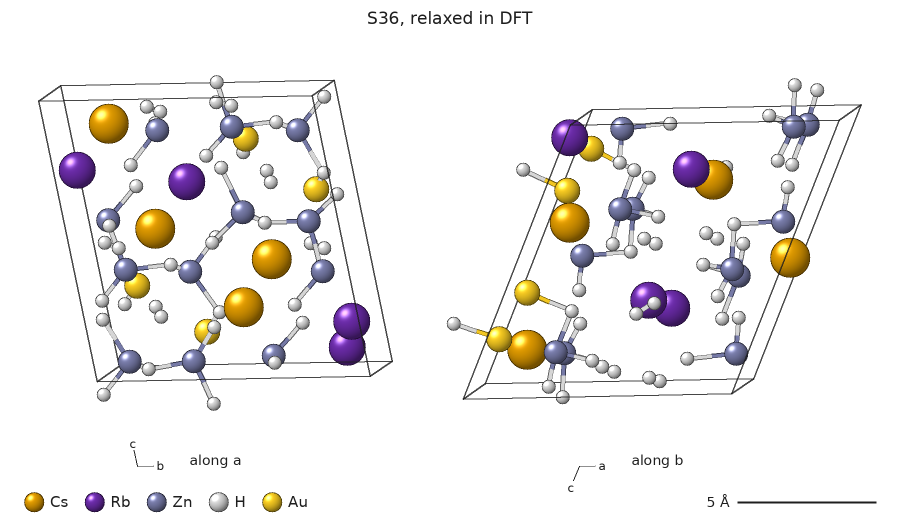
S36, relaxed in DFT, seen along a (left) and along b (right), with its conventional cell outlined. The bonds of Cs and Rb are left out.

Volume 16.14 Å³/atom. Energy +1.4 meV/atom above DFT's lowest, where the learned potential had +1.9 above its own lowest of these.
On the final k-mesh, 3×3×3, the largest force is 0.040 eV/Å.
The gap is 0.87 eV, and direct to within 0.005 eV.
The valence top lies at k = (-0.333, 0.333, 0.333) in the calculated cell's axes, and is, by the weights at the k-mesh's own edge, 39% Zn p, 33% Au p, 10% Zn s, 6% Zn d and 4% H s. Its inverse masses along x, y and z are 0.32, 5.66 and 5.12 per electron mass.
The conduction bottom lies at k = (0.000, 0.000, 0.000) in the calculated cell's axes, and is, by the weights at the k-mesh's own edge, 32% Au d, 27% Zn p, 17% Zn s, 6% Au p and 4% Au s. Its inverse masses along x, y and z are 0.24, 7.38 and 5.19 per electron mass.
The relaxation and the bands in r²SCAN+rVV10 took 10662 s on 60 CPU cores (Intel(R) Xeon(R) Processor), not counting earlier runs of it.
In our DFT code, on that code's own k-mesh, r²SCAN without rVV10 gives a gap of 0.87 eV and the hybrid with 15.0% exact exchange 1.39 eV. That share is 1/ε∞, with ε∞ = 6.67 from r²SCAN's linear response for a separately relaxed structure of the compound. Adding the shift gives 1.39 eV.
The density of states per eV and atom, smeared by 0.1 eV, against the energy in eV from the valence top. An orbital's share counts only what lies in the atoms' spheres. Energies with no states are left out. Columns: total, H s, Zn p, Zn d, Rb d, Cs d, Au d.
-8.0: 0.73 0.15 0.00 0.41 0.00 0.00 0.01
-7.8: 1.55 0.14 0.01 1.17 0.00 0.00 0.04
-7.6: 1.88 0.10 0.01 1.55 0.00 0.00 0.04
-7.4: 1.62 0.03 0.00 1.44 0.00 0.00 0.03
-7.2: 1.78 0.02 0.00 1.61 0.00 0.00 0.03
-7.0: 1.37 0.01 0.00 1.23 0.00 0.00 0.01
-6.8: 0.45 0.01 0.00 0.38 0.00 0.00 0.01
-6.6: 0.30 0.02 0.00 0.19 0.00 0.00 0.02
-6.4: 0.18 0.01 0.00 0.09 0.00 0.00 0.02
-6.2: 0.23 0.02 0.01 0.09 0.00 0.00 0.04
-6.0: 0.11 0.01 0.00 0.03 0.00 0.00 0.03
-5.8: 0.23 0.01 0.01 0.06 0.00 0.00 0.09
-5.6: 0.13 0.01 0.00 0.02 0.00 0.00 0.05
-5.4: 0.24 0.01 0.01 0.03 0.00 0.00 0.11
-5.2: 0.38 0.03 0.01 0.04 0.00 0.00 0.18
-5.0: 0.43 0.03 0.01 0.04 0.00 0.00 0.23
-4.8: 0.52 0.02 0.02 0.04 0.00 0.00 0.32
-4.6: 0.43 0.01 0.01 0.03 0.00 0.00 0.28
-4.4: 0.53 0.02 0.01 0.02 0.00 0.00 0.35
-4.2: 0.45 0.01 0.01 0.02 0.00 0.00 0.31
-4.0: 0.36 0.03 0.02 0.03 0.00 0.00 0.17
-3.8: 0.32 0.04 0.02 0.03 0.00 0.00 0.10
-3.6: 0.21 0.03 0.01 0.02 0.00 0.00 0.05
-3.4: 0.11 0.01 0.01 0.01 0.00 0.00 0.03
-3.2: 0.24 0.03 0.03 0.02 0.00 0.00 0.04
-3.0: 0.29 0.06 0.03 0.03 0.00 0.00 0.02
-2.8: 0.53 0.12 0.06 0.06 0.00 0.00 0.04
-2.6: 0.36 0.08 0.04 0.04 0.00 0.00 0.03
-2.4: 0.15 0.03 0.02 0.02 0.00 0.00 0.01
-2.2: 0.18 0.03 0.03 0.01 0.00 0.00 0.02
-2.0: 0.16 0.02 0.02 0.01 0.00 0.00 0.01
-1.8: 0.21 0.03 0.03 0.01 0.00 0.00 0.02
-1.6: 0.12 0.02 0.02 0.01 0.00 0.00 0.01
-1.4: 0.05 0.01 0.01 0.00 0.00 0.00 0.00
-1.2: 0.04 0.00 0.01 0.00 0.00 0.00 0.00
-1.0: 0.07 0.01 0.01 0.00 0.00 0.00 0.00
-0.8: 0.01 0.00 0.00 0.00 0.00 0.00 0.00
-0.6: 0.05 0.00 0.01 0.00 0.00 0.00 0.00
-0.4: 0.06 0.00 0.01 0.00 0.00 0.00 0.00
-0.2: 0.02 0.00 0.00 0.00 0.00 0.00 0.00
0.0: 0.03 0.00 0.01 0.00 0.00 0.00 0.00
0.8: 0.02 0.00 0.00 0.00 0.00 0.00 0.00
1.0: 0.05 0.00 0.01 0.00 0.00 0.00 0.01
1.2: 0.11 0.00 0.01 0.00 0.00 0.00 0.00
1.4: 0.14 0.00 0.01 0.00 0.00 0.00 0.01
1.6: 0.16 0.00 0.01 0.00 0.00 0.00 0.01
1.8: 0.12 0.00 0.01 0.00 0.00 0.00 0.00
2.0: 0.17 0.00 0.01 0.00 0.00 0.01 0.01
2.2: 0.16 0.01 0.01 0.00 0.00 0.01 0.01
2.4: 0.20 0.01 0.01 0.01 0.00 0.01 0.01
2.6: 0.26 0.01 0.01 0.01 0.01 0.01 0.01
2.8: 0.27 0.01 0.01 0.01 0.01 0.01 0.01
3.0: 0.28 0.01 0.01 0.01 0.01 0.02 0.01
3.2: 0.34 0.01 0.02 0.01 0.01 0.02 0.01
3.4: 0.39 0.01 0.02 0.01 0.01 0.03 0.01
3.6: 0.39 0.01 0.02 0.01 0.01 0.03 0.01
3.8: 0.35 0.01 0.02 0.01 0.01 0.02 0.01
4.0: 0.43 0.02 0.02 0.01 0.02 0.03 0.01
4.2: 0.43 0.02 0.02 0.01 0.02 0.04 0.01
4.4: 0.43 0.02 0.02 0.01 0.02 0.04 0.01
4.6: 0.46 0.02 0.02 0.01 0.02 0.04 0.01
4.8: 0.43 0.02 0.02 0.01 0.02 0.04 0.01
5.0: 0.46 0.02 0.02 0.01 0.03 0.05 0.01
5.2: 0.48 0.02 0.02 0.01 0.03 0.05 0.01
5.4: 0.43 0.02 0.02 0.01 0.03 0.05 0.01
5.6: 0.44 0.02 0.02 0.01 0.04 0.05 0.01
5.8: 0.44 0.02 0.02 0.01 0.04 0.05 0.01
6.0: 0.45 0.02 0.02 0.01 0.04 0.05 0.01
6.2: 0.44 0.02 0.02 0.01 0.04 0.05 0.01
6.4: 0.44 0.02 0.02 0.01 0.05 0.05 0.01
6.6: 0.48 0.02 0.02 0.01 0.05 0.05 0.01
6.8: 0.46 0.02 0.02 0.01 0.05 0.05 0.01
7.0: 0.50 0.02 0.03 0.01 0.06 0.05 0.01
7.2: 0.48 0.02 0.03 0.01 0.06 0.05 0.01
7.4: 0.46 0.02 0.02 0.01 0.06 0.04 0.01
7.6: 0.42 0.02 0.02 0.01 0.06 0.04 0.01

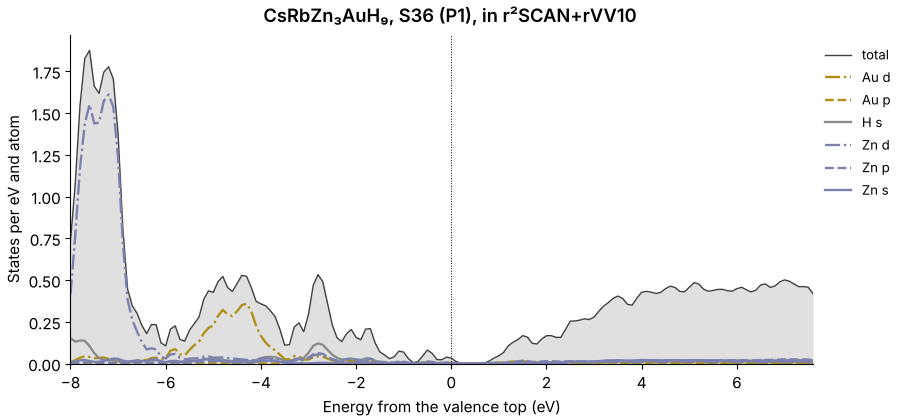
Density of states of S36, smeared by 0.1 eV. The gap on the k-mesh is 0.87 eV. The valence top has most weight on Zn p, and the conduction bottom on Au d. No bands along a path were calculated for this cell of 60 atoms.

S395, an ordered state, has 30 atoms in the cell that was calculated.
Relaxed:
P1; a 7.939, b 8.095, c 9.095, α 73.9, β 71.6, γ 62.4
Cs 0.777 0.150 0.021
Cs 0.245 0.299 0.462
Rb 0.245 0.741 0.996
Rb 0.684 0.657 0.554
Zn 0.447 0.900 0.227
Zn 0.586 0.552 0.226
Zn 0.939 0.498 0.151
Zn 0.491 0.040 0.794
Zn 0.020 0.473 0.865
Zn 0.384 0.382 0.799
H 0.780 0.101 0.394
H 0.042 0.728 0.527
H 0.104 0.984 0.682
H 0.034 0.753 0.443
H 0.731 0.045 0.385
H 0.018 0.969 0.683
H 0.426 0.702 0.356
H 0.783 0.412 0.305
H 0.541 0.977 0.310
H 0.395 0.958 0.716
H 0.190 0.557 0.730
H 0.518 0.233 0.664
H 0.191 0.054 0.230
H 0.482 0.447 0.188
H 0.007 0.596 0.240
H 0.749 0.883 0.784
H 0.516 0.463 0.829
H 0.943 0.400 0.764
Au 0.246 0.186 0.047
Au 0.699 0.764 0.974
Cs has 7 or 11 H at 2.85–3.43 Å (uncounted ones from 3.47); Rb has 5 or 10 H at 2.70–3.23 Å; Zn has 2 or 3 H at 1.58–1.83 Å; Au has 1 H at 1.75 Å; H–H contacts of 0.75 Å.
By those neighbours, the Cs polyhedra share corners and faces with one another and form chains; the Rb polyhedra share corners and edges with one another and form chains; the Zn polyhedra share corners with one another and form isolated groups; no two Au share an anion. All the bonds between cations and anions together form a three-dimensional network.
Volume 16.18 Å³/atom. Energy +12.4 meV/atom above DFT's lowest, where the learned potential had +13.4 above its own lowest of these.
On the final k-mesh, 4×4×3, the largest force is 0.048 eV/Å.
The gap is 0.51 eV, and the smallest direct one 0.56 eV.
The valence top lies at V, off the k-mesh, whose own highest filled level is 35% Zn p, 28% Au p, 13% Zn s, 6% H s and 6% Zn d. At V the inverse masses along x, y and z are 4.55, 9.15 and 0.34 per electron mass.
The conduction bottom lies at Z, and is, by the weights at the k-mesh's own edge, 25% Zn p, 19% Au d, 18% Zn s, 12% Au p and 8% Zn d. Its inverse masses along x, y and z are 3.28, 6.23 and 0.19 per electron mass.
The relaxation and the bands in r²SCAN+rVV10 took 76.82 CPU core-hours.
In our DFT code, on that code's own k-mesh, r²SCAN without rVV10 gives a gap of 1.39 eV and the hybrid with 15.0% exact exchange 1.92 eV. That share is 1/ε∞, with ε∞ = 6.67 from r²SCAN's linear response for a separately relaxed structure of the compound. Adding the shift gives 1.03 eV.

S54, an ordered state of polymorph S67, has 60 atoms in the cell that was calculated.
Relaxed:
P1; a 10.059, b 10.168, c 10.775, α 96.2, β 107.1, γ 108.5
Cs 0.974 0.333 0.531
Cs 0.519 0.426 0.679
Cs 0.594 0.556 0.239
Cs 0.519 0.928 0.167
Rb 0.096 0.149 0.848
Rb 0.591 0.050 0.735
Rb 0.012 0.852 0.052
Rb 0.121 0.649 0.363
Zn 0.846 0.121 0.058
Zn 0.812 0.355 0.069
Zn 0.924 0.407 0.889
Zn 0.263 0.853 0.828
Zn 0.174 0.084 0.525
Zn 0.304 0.125 0.358
Zn 0.830 0.649 0.590
Zn 0.814 0.881 0.545
Zn 0.937 0.896 0.370
Zn 0.268 0.355 0.339
Zn 0.173 0.585 0.033
Zn 0.285 0.617 0.851
H 0.690 0.629 0.976
H 0.450 0.315 0.951
H 0.506 0.738 0.711
H 0.413 0.368 0.940
H 0.645 0.675 0.959
H 0.629 0.261 0.236
H 0.693 0.175 0.032
H 0.758 0.403 0.922
H 0.820 0.001 0.936
H 0.419 0.301 0.376
H 0.355 0.102 0.517
H 0.293 0.988 0.939
H 0.835 0.614 0.755
H 0.818 0.448 0.199
H 0.863 0.281 0.760
H 0.268 0.899 0.669
H 0.290 0.500 0.746
H 0.212 0.210 0.648
H 0.665 0.107 0.488
H 0.468 0.827 0.456
H 0.569 0.245 0.267
H 0.427 0.876 0.437
H 0.611 0.144 0.463
H 0.561 0.746 0.675
H 0.689 0.717 0.546
H 0.759 0.881 0.379
H 0.776 0.502 0.486
H 0.408 0.792 0.868
H 0.346 0.600 0.013
H 0.295 0.484 0.453
H 0.842 0.044 0.204
H 0.811 0.013 0.635
H 0.901 0.763 0.254
H 0.273 0.418 0.186
H 0.310 0.013 0.249
H 0.218 0.716 0.155
Au 0.034 0.128 0.284
Au 0.073 0.851 0.610
Au 0.025 0.639 0.802
Au 0.079 0.350 0.116
Cs has 7 to 14 H at 2.83–3.49 Å (uncounted ones from 3.51); Rb has 6 to 13 H at 2.77–3.40 Å (uncounted ones from 3.40); Zn has 2 or 3 H at 1.57–1.84 Å; Au has 1 H at 1.74–1.75 Å; H–H contacts of 0.75 Å.
By those neighbours, the Cs polyhedra share corners, edges and faces with one another and form a three-dimensional network; the Rb polyhedra share corners, edges and faces with one another and form chains; the Zn polyhedra share corners with one another and form isolated groups; no two Au share an anion. All the bonds between cations and anions together form a three-dimensional network.
Volume 16.23 Å³/atom. Energy +2.7 meV/atom above DFT's lowest, where the learned potential had +2.2 above its own lowest of these.
On the final k-mesh, 3×3×3, the largest force is 0.032 eV/Å.
The gap is 0.86 eV, and the smallest direct one 0.87 eV.
The valence top lies at k = (-0.333, 0.333, 0.333) in the calculated cell's axes, and is, by the weights at the k-mesh's own edge, 39% Zn p, 33% Au p, 11% Zn s, 6% Zn d and 4% H s. Its inverse masses along x, y and z are 0.36, 5.72 and 5.10 per electron mass.
The conduction bottom lies at k = (0.000, 0.000, 0.000) in the calculated cell's axes, and is, by the weights at the k-mesh's own edge, 29% Au d, 27% Zn p, 16% Zn s, 7% Au p and 4% H s. Its inverse masses along x, y and z are 0.18, 6.97 and 4.80 per electron mass.
The relaxation and the bands in r²SCAN+rVV10 took 4236 s on 60 CPU cores (AMD EPYC), not counting earlier runs of it.
In our DFT code, on that code's own k-mesh, r²SCAN without rVV10 gives a gap of 0.86 eV and the hybrid with 15.0% exact exchange 1.39 eV. That share is 1/ε∞, with ε∞ = 6.67 from r²SCAN's linear response for a separately relaxed structure of the compound. Adding the shift gives 1.38 eV.

S62, an ordered state of polymorph S15, has 30 atoms in the cell that was calculated.
Its relaxation, from the learned potential's structure, with the volume in Å³/atom, the pressure in GPa, the largest force in eV/Å and the energy in meV/atom above the last step's:
16.317 -0.41 0.197 +8.11
15.993 -0.13 0.198 +8.38
16.266 -0.04 0.193 +6.54
16.299 -0.05 0.566 +6.90
16.336 -0.03 0.190 +6.58
16.292 -0.05 0.241 +6.33
16.282 -0.08 0.133 +6.43
16.266 -0.03 0.196 +6.30
16.265 -0.05 0.086 +6.28
16.269 0.00 0.068 +6.27
16.296 +0.70 0.051 +6.26
16.538 -0.47 1.738 +8.90
16.570 -0.47 1.069 +8.08
16.467 -0.32 0.510 +6.77
16.545 -0.33 0.386 +6.77
16.473 -0.23 0.378 +6.46
16.320 -0.09 0.442 +6.44
16.372 +0.52 0.036 +6.27
16.431 -0.18 0.043 +6.32
16.422 -0.08 0.017 +6.30
16.422 -0.09 0.162 +1.13
16.096 +0.20 0.176 +1.21
16.245 +0.03 0.166 +0.15
16.309 -0.13 0.678 +0.49
16.362 -0.13 0.224 +0.17
16.300 -0.09 0.134 -0.02
16.205 +0.04 0.034 0.00
Relaxed:
P1; a 7.053, b 7.785, c 9.145, α 87.2, β 76.0, γ 87.1
Cs 0.889 0.200 0.994
Cs 0.599 0.244 0.521
Rb 0.902 0.712 0.103
Rb 0.205 0.682 0.594
Zn 0.363 0.938 0.839
Zn 0.609 0.692 0.809
Zn 0.348 0.482 0.932
Zn 0.429 0.978 0.272
Zn 0.443 0.444 0.178
Zn 0.191 0.230 0.306
H 0.931 0.381 0.674
H 0.837 0.635 0.459
H 0.946 0.975 0.524
H 0.904 0.565 0.419
H 0.999 0.317 0.626
H 0.871 0.929 0.584
H 0.535 0.852 0.689
H 0.520 0.513 0.755
H 0.150 0.939 0.808
H 0.267 0.069 0.425
H 0.279 0.411 0.361
H 0.646 0.956 0.297
H 0.443 0.156 0.840
H 0.836 0.683 0.800
H 0.143 0.493 0.885
H 0.318 0.770 0.275
H 0.967 0.237 0.311
H 0.652 0.444 0.220
Au 0.392 0.161 0.036
Au 0.393 0.762 0.078
Cs has 7 or 13 H at 2.83–3.42 Å (uncounted ones from 3.51); Rb has 7 or 14 H at 2.80–3.33 Å; Zn has 2 or 3 H at 1.57–1.83 Å; Au has 1 H at 1.74–1.75 Å; H–H contacts of 0.75 Å.
By those neighbours, the Cs polyhedra share edges and faces with one another and form chains; the Rb polyhedra share edges and faces with one another and form chains; the Zn polyhedra share corners with one another and form isolated groups; no two Au share an anion. All the bonds between cations and anions together form a three-dimensional network.

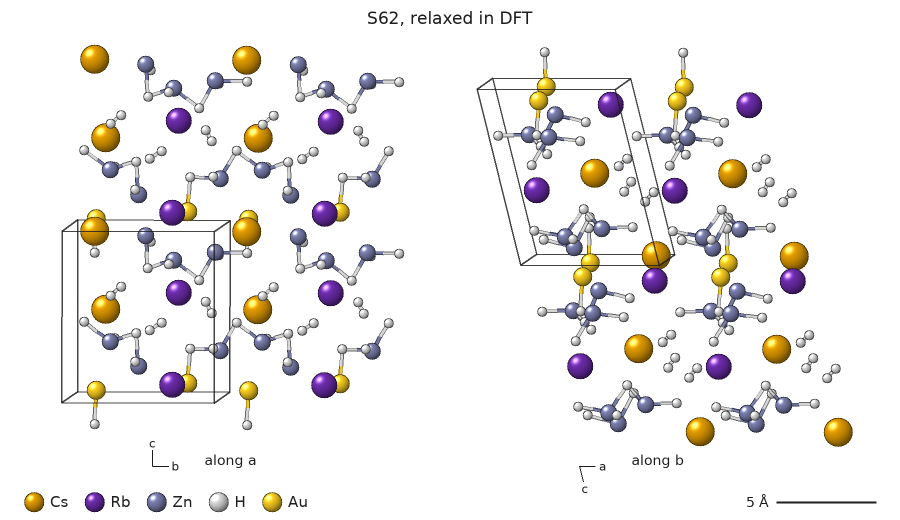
S62, relaxed in DFT, seen along a (left) and along b (right), with its conventional cell outlined. The bonds of Cs and Rb are left out.

Volume 16.20 Å³/atom. Energy +1.2 meV/atom above DFT's lowest, where the learned potential had +2.4 above its own lowest of these.
On the final k-mesh, 4×3×3, the largest force is 0.033 eV/Å.
The gap is 0.79 eV, and direct.
The valence top lies at V, off the k-mesh, whose own highest filled level is 34% Zn p, 24% Au p, 11% Zn s, 9% H s and 8% Au d. At V the inverse masses along x, y and z are 0.44, 11.24 and 0.57 per electron mass.
The conduction bottom lies at V, off the k-mesh, whose own lowest empty level is 29% Au p, 16% Zn p, 12% H s, 11% Zn d and 8% Cs d. At V the inverse masses along x, y and z are 0.07, 12.08 and 0.46 per electron mass.
The relaxation and the bands in r²SCAN+rVV10 took 115.27 CPU core-hours.
In our DFT code, on that code's own k-mesh, r²SCAN without rVV10 gives a gap of 0.81 eV and the hybrid with 15.0% exact exchange 1.43 eV. That share is 1/ε∞, with ε∞ = 6.67 from r²SCAN's linear response for a separately relaxed structure of the compound. Adding the shift gives 1.40 eV.
The bands nearest the valence top, in eV from it:
Γ: -2.24 -1.76 -1.20 -1.01 2.01 2.86 2.92 3.08
X: -2.29 -1.74 -1.26 -1.04 2.07 2.41 2.62 2.89
Y: -2.25 -1.66 -1.41 0.37 1.43 2.00 2.38 2.85
Z: -1.91 -1.83 -1.11 -1.04 1.61 2.27 2.91 2.97
R: -2.03 -1.57 -1.29 0.42 1.27 1.70 2.22 2.69
T: -2.02 -1.49 -1.33 0.28 1.40 1.56 2.16 2.77
U: -2.01 -1.73 -1.35 -1.07 1.54 2.52 2.72 3.10
V: -2.31 -1.66 -1.28 0.48 1.27 1.96 2.16 3.24
0.5 of the way from Γ to X: -2.26 -1.76 -1.25 -1.00 2.03 2.66 2.80 2.84
0.5 of the way from Y to Γ: -2.25 -1.74 -1.38 -0.36 1.97 2.37 2.64 2.95
0.5 of the way from Γ to Z: -2.13 -1.80 -1.16 -1.03 1.81 2.60 2.96 3.05
0.5 of the way from R to Γ: -2.13 -1.81 -1.31 -0.43 1.92 2.28 2.69 2.79
0.5 of the way from Γ to T: -2.10 -1.75 -1.33 -0.38 1.85 2.31 2.61 2.90
0.5 of the way from U to Γ: -2.15 -1.77 -1.29 -1.02 1.79 2.62 2.96 3.08
0.5 of the way from Γ to V: -2.28 -1.79 -1.30 -0.41 2.04 2.31 2.42 2.81
The density of states per eV and atom, smeared by 0.1 eV, against the energy in eV from the valence top. An orbital's share counts only what lies in the atoms' spheres. Energies with no states are left out. Columns: total, H s, Zn p, Zn d, Cs d, Au d.
-8.0: 0.62 0.11 0.01 0.25 0.00 0.04
-7.8: 1.03 0.15 0.01 0.60 0.00 0.02
-7.6: 0.74 0.16 0.00 0.41 0.00 0.01
-7.4: 1.53 0.13 0.01 1.18 0.00 0.03
-7.2: 1.89 0.11 0.01 1.55 0.00 0.04
-7.0: 1.62 0.03 0.00 1.44 0.00 0.03
-6.8: 1.75 0.02 0.00 1.59 0.00 0.03
-6.6: 1.42 0.02 0.00 1.27 0.00 0.01
-6.4: 0.47 0.01 0.00 0.40 0.00 0.01
-6.2: 0.29 0.02 0.00 0.19 0.00 0.02
-6.0: 0.17 0.01 0.00 0.08 0.00 0.02
-5.8: 0.26 0.02 0.01 0.09 0.00 0.04
-5.6: 0.07 0.00 0.00 0.02 0.00 0.02
-5.4: 0.27 0.01 0.01 0.07 0.00 0.11
-5.2: 0.13 0.01 0.00 0.02 0.00 0.04
-5.0: 0.22 0.01 0.01 0.03 0.00 0.10
-4.8: 0.39 0.03 0.01 0.04 0.00 0.18
-4.6: 0.41 0.02 0.01 0.03 0.00 0.22
-4.4: 0.56 0.03 0.02 0.04 0.00 0.34
-4.2: 0.42 0.01 0.01 0.03 0.00 0.28
-4.0: 0.56 0.02 0.01 0.03 0.00 0.38
-3.8: 0.44 0.01 0.01 0.02 0.00 0.30
-3.6: 0.33 0.03 0.01 0.03 0.00 0.16
-3.4: 0.33 0.04 0.02 0.03 0.00 0.10
-3.2: 0.22 0.03 0.01 0.02 0.00 0.06
-3.0: 0.11 0.01 0.01 0.01 0.00 0.02
-2.8: 0.26 0.03 0.03 0.02 0.00 0.05
-2.6: 0.29 0.06 0.03 0.03 0.00 0.03
-2.4: 0.52 0.12 0.06 0.05 0.00 0.04
-2.2: 0.39 0.09 0.04 0.04 0.00 0.03
-2.0: 0.13 0.03 0.01 0.01 0.00 0.01
-1.8: 0.17 0.03 0.03 0.01 0.00 0.02
-1.6: 0.16 0.02 0.03 0.01 0.00 0.01
-1.4: 0.18 0.03 0.03 0.01 0.00 0.02
-1.2: 0.16 0.02 0.02 0.01 0.00 0.01
-1.0: 0.10 0.01 0.02 0.00 0.00 0.00
-0.8: 0.01 0.00 0.00 0.00 0.00 0.00
-0.2: 0.08 0.00 0.01 0.00 0.00 0.00
0.0: 0.13 0.01 0.02 0.00 0.00 0.01
0.2: 0.01 0.00 0.00 0.00 0.00 0.00
1.4: 0.01 0.00 0.00 0.00 0.00 0.00
1.6: 0.10 0.00 0.01 0.00 0.00 0.00
1.8: 0.24 0.01 0.03 0.01 0.00 0.01
2.0: 0.19 0.01 0.02 0.01 0.00 0.01
2.2: 0.10 0.00 0.01 0.00 0.00 0.00
2.4: 0.15 0.00 0.01 0.00 0.01 0.00
2.6: 0.13 0.00 0.01 0.00 0.00 0.00
2.8: 0.19 0.01 0.01 0.01 0.01 0.01
3.0: 0.25 0.01 0.01 0.01 0.01 0.01
3.2: 0.28 0.01 0.01 0.01 0.01 0.01
3.4: 0.29 0.01 0.01 0.01 0.02 0.01
3.6: 0.28 0.01 0.01 0.01 0.02 0.01
3.8: 0.40 0.01 0.02 0.01 0.03 0.01
4.0: 0.43 0.01 0.02 0.01 0.03 0.01
4.2: 0.37 0.01 0.02 0.01 0.02 0.01
4.4: 0.36 0.01 0.01 0.01 0.03 0.01
4.6: 0.40 0.02 0.02 0.01 0.03 0.01
4.8: 0.48 0.02 0.02 0.01 0.04 0.01
5.0: 0.49 0.02 0.02 0.01 0.04 0.01
5.2: 0.43 0.02 0.02 0.01 0.04 0.01
5.4: 0.45 0.02 0.02 0.01 0.04 0.01
5.6: 0.47 0.02 0.02 0.01 0.05 0.01
5.8: 0.45 0.02 0.02 0.01 0.05 0.01
6.0: 0.42 0.02 0.02 0.01 0.04 0.01

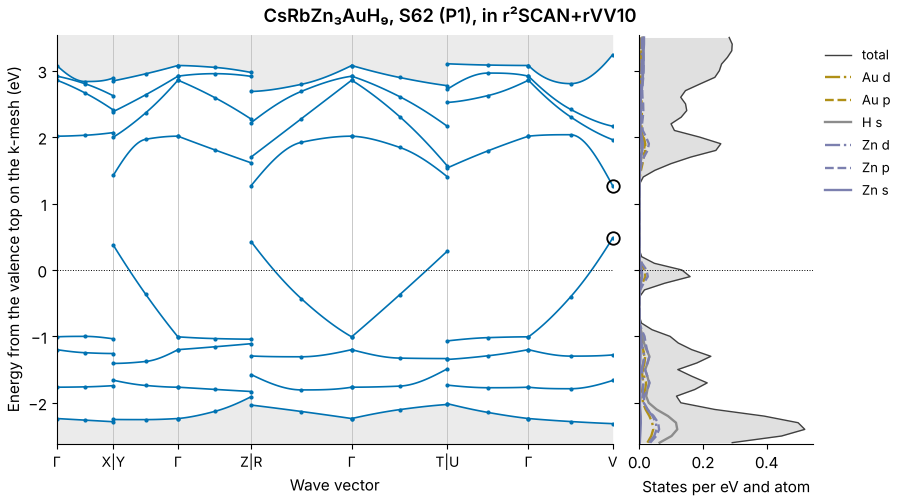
Bands and density of states of S62, in its cell of 30 atoms. The gap is 0.79 eV and direct. The valence top lies at V and the conduction bottom at V. On the k-mesh, which misses both, the highest filled level has most weight on Zn p, and the lowest empty one on Au p. Dots are calculated levels and lines join them in order of energy; only 8 bands round the valence top were kept, and any others lie in the grey areas. Rings mark the band edges.

S67, an ordered state, has 60 atoms in the cell that was calculated.
Its relaxation, from the learned potential's structure, with the volume in Å³/atom, the pressure in GPa, the largest force in eV/Å and the energy in meV/atom above the last step's:
16.319 -0.42 0.186 +2.66
15.995 -0.18 0.186 +2.98
16.297 -0.17 0.156 +1.43
16.313 -0.05 0.269 +1.46
16.356 -0.02 0.153 +1.15
16.362 -0.16 0.229 +0.99
16.276 -0.12 0.130 +0.84
16.276 -0.17 0.130 +0.86
15.952 +0.23 0.130 +1.10
16.203 +0.05 1.310 +1.92
16.158 -0.14 0.402 +0.89
16.124 +0.24 0.239 +0.76
16.154 +0.02 0.149 +0.59
16.199 -0.09 0.471 +0.57
16.190 -0.16 0.380 +0.48
16.151 -0.23 0.243 +0.40
16.087 +0.01 0.125 +0.30
16.073 -0.03 0.238 +0.23
16.043 -0.22 0.810 +0.71
16.046 -0.59 0.237 +0.24
15.937 -0.04 0.243 +0.20
15.973 +0.05 0.202 +0.11
16.034 -0.02 0.080 +0.08
16.035 -0.17 0.390 +0.13
15.980 -0.09 0.082 +0.05
15.980 -0.18 0.082 +0.05
15.662 +0.19 0.087 +0.42
15.949 -0.07 0.674 +0.17
15.944 -0.01 0.157 +0.09
15.975 +0.06 0.079 +0.01
16.065 -0.06 0.091 +0.05
16.061 +0.17 0.056 +0.02
16.178 -0.30 0.224 +0.36
16.117 -0.10 0.057 +0.06
16.134 -0.26 0.036 +0.06
15.975 -0.29 0.079 +0.01
15.657 +0.36 0.073 +0.39
15.889 -0.05 0.194 +0.10
15.891 -0.01 0.035 +0.03
15.926 -0.28 0.027 0.00
15.910 0.00 0.054 +0.01
15.922 +0.04 0.061 0.00
15.931 +0.02 0.036 0.00
15.936 0.00 0.043 0.00
The relaxation didn't finish. Its last structure:
P1; a 10.014, b 10.086, c 10.700, α 96.4, β 108.2, γ 107.1
Cs 0.948 0.329 0.523
Cs 0.519 0.424 0.678
Cs 0.157 0.659 0.388
Cs 0.585 0.565 0.233
Rb 0.095 0.147 0.853
Rb 0.586 0.045 0.737
Rb 0.009 0.842 0.058
Rb 0.519 0.945 0.175
Zn 0.841 0.128 0.065
Zn 0.827 0.373 0.085
Zn 0.920 0.418 0.893
Zn 0.263 0.861 0.847
Zn 0.170 0.088 0.537
Zn 0.295 0.094 0.367
Zn 0.821 0.659 0.592
Zn 0.809 0.894 0.545
Zn 0.935 0.901 0.375
Zn 0.285 0.329 0.319
Zn 0.186 0.571 0.018
Zn 0.278 0.616 0.825
H 0.685 0.642 0.969
H 0.461 0.295 0.958
H 0.478 0.729 0.684
H 0.420 0.346 0.941
H 0.644 0.693 0.954
H 0.632 0.262 0.231
H 0.696 0.193 0.034
H 0.772 0.437 0.945
H 0.817 0.003 0.944
H 0.421 0.253 0.363
H 0.350 0.097 0.534
H 0.288 0.985 0.968
H 0.833 0.626 0.760
H 0.830 0.455 0.221
H 0.836 0.290 0.760
H 0.264 0.925 0.694
H 0.275 0.535 0.689
H 0.206 0.223 0.653
H 0.653 0.110 0.487
H 0.504 0.839 0.451
H 0.574 0.250 0.264
H 0.452 0.879 0.426
H 0.601 0.149 0.461
H 0.536 0.741 0.651
H 0.684 0.735 0.548
H 0.755 0.892 0.377
H 0.756 0.508 0.490
H 0.409 0.796 0.878
H 0.333 0.551 0.965
H 0.350 0.481 0.420
H 0.841 0.064 0.218
H 0.811 0.030 0.635
H 0.899 0.766 0.259
H 0.272 0.362 0.151
H 0.293 0.958 0.276
H 0.270 0.699 0.151
Au 0.037 0.132 0.288
Au 0.068 0.857 0.623
Au 0.022 0.645 0.802
Au 0.083 0.344 0.109
Cs has 8 to 14 H at 2.97–3.56 Å (uncounted ones from 3.58); Rb has 8 or 12 H at 2.78–3.29 Å; Zn has 2 or 3 H at 1.58–1.84 Å; Au has 1 H at 1.75–1.76 Å; H–H contacts of 0.75 Å.
By those neighbours, the Cs polyhedra share corners, edges and faces with one another and form sheets; the Rb polyhedra share corners, edges and faces with one another and form chains; the Zn polyhedra share corners with one another and form isolated groups; no two Au share an anion. All the bonds between cations and anions together form a three-dimensional network.

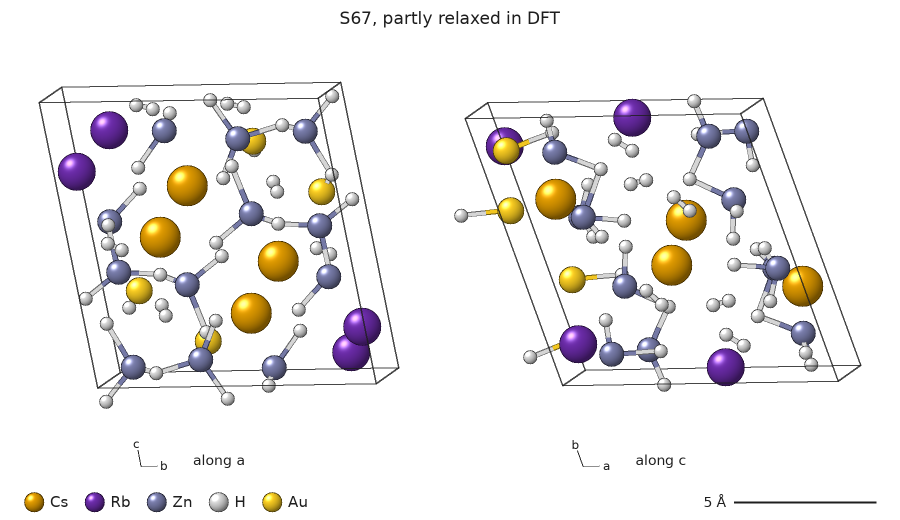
S67, partly relaxed in DFT, seen along a (left) and along c (right), with its conventional cell outlined. The bonds of Cs and Rb are left out.

Volume 15.94 Å³/atom. Energy +1.6 meV/atom above DFT's lowest, where the learned potential had +2.4 above its own lowest of these.
On the final k-mesh, 3×3×3, the largest force is 0.044 eV/Å.
The gap is 0.82 eV, and the smallest direct one 0.85 eV.
The valence top lies at k = (-0.333, 0.333, 0.333) in the calculated cell's axes, and is, by the weights at the k-mesh's own edge, 38% Zn p, 33% Au p, 11% Zn s, 6% Zn d and 4% H s. Its inverse masses along x, y and z are 0.33, 5.48 and 4.87 per electron mass.
The conduction bottom lies at k = (0.000, 0.000, 0.000) in the calculated cell's axes, and is, by the weights at the k-mesh's own edge, 29% Au d, 27% Zn p, 15% Zn s, 9% Au p and 4% H s. Its inverse masses along x, y and z are 0.44, 6.50 and 4.40 per electron mass.
The relaxation and the bands in r²SCAN+rVV10 took 11470 s on 60 CPU cores (Intel(R) Xeon(R) Processor), not counting earlier runs of it.
In our DFT code, on that code's own k-mesh, r²SCAN without rVV10 gives a gap of 0.83 eV and the hybrid with 15.0% exact exchange 1.36 eV. That share is 1/ε∞, with ε∞ = 6.67 from r²SCAN's linear response for a separately relaxed structure of the compound. Adding the shift gives 1.36 eV.
The density of states per eV and atom, smeared by 0.1 eV, against the energy in eV from the valence top. An orbital's share counts only what lies in the atoms' spheres. Energies with no states are left out. Columns: total, H s, Zn p, Zn d, Rb d, Cs d, Au d.
-8.0: 1.08 0.16 0.00 0.71 0.00 0.00 0.02
-7.8: 1.51 0.12 0.01 1.17 0.00 0.00 0.04
-7.6: 1.74 0.09 0.01 1.46 0.00 0.00 0.04
-7.4: 1.69 0.04 0.00 1.50 0.00 0.00 0.04
-7.2: 1.66 0.02 0.00 1.51 0.00 0.00 0.02
-7.0: 1.17 0.01 0.00 1.04 0.00 0.00 0.01
-6.8: 0.46 0.01 0.00 0.38 0.00 0.00 0.01
-6.6: 0.29 0.02 0.00 0.18 0.00 0.00 0.02
-6.4: 0.18 0.01 0.00 0.08 0.00 0.00 0.02
-6.2: 0.21 0.02 0.00 0.07 0.00 0.00 0.03
-6.0: 0.11 0.01 0.00 0.03 0.00 0.00 0.03
-5.8: 0.23 0.01 0.01 0.06 0.00 0.00 0.09
-5.6: 0.17 0.01 0.01 0.03 0.00 0.00 0.07
-5.4: 0.29 0.02 0.01 0.04 0.00 0.00 0.13
-5.2: 0.34 0.02 0.01 0.04 0.00 0.00 0.17
-5.0: 0.47 0.03 0.02 0.04 0.00 0.00 0.27
-4.8: 0.50 0.02 0.02 0.04 0.00 0.00 0.30
-4.6: 0.47 0.02 0.01 0.03 0.00 0.00 0.30
-4.4: 0.51 0.02 0.01 0.02 0.00 0.00 0.35
-4.2: 0.43 0.02 0.01 0.02 0.00 0.00 0.28
-4.0: 0.34 0.03 0.02 0.03 0.00 0.00 0.14
-3.8: 0.30 0.04 0.02 0.03 0.00 0.00 0.09
-3.6: 0.16 0.02 0.01 0.01 0.00 0.00 0.04
-3.4: 0.11 0.01 0.01 0.01 0.00 0.00 0.03
-3.2: 0.26 0.04 0.03 0.02 0.00 0.00 0.04
-3.0: 0.43 0.10 0.05 0.04 0.00 0.00 0.04
-2.8: 0.47 0.11 0.06 0.05 0.00 0.00 0.04
-2.6: 0.27 0.06 0.03 0.03 0.00 0.00 0.02
-2.4: 0.14 0.03 0.02 0.01 0.00 0.00 0.01
-2.2: 0.18 0.03 0.03 0.01 0.00 0.00 0.02
-2.0: 0.16 0.02 0.02 0.01 0.00 0.00 0.02
-1.8: 0.21 0.03 0.03 0.01 0.00 0.00 0.02
-1.6: 0.12 0.02 0.02 0.01 0.00 0.00 0.01
-1.4: 0.05 0.01 0.01 0.00 0.00 0.00 0.00
-1.2: 0.04 0.00 0.01 0.00 0.00 0.00 0.00
-1.0: 0.07 0.01 0.01 0.00 0.00 0.00 0.00
-0.6: 0.05 0.00 0.01 0.00 0.00 0.00 0.00
-0.4: 0.06 0.00 0.01 0.00 0.00 0.00 0.00
-0.2: 0.02 0.00 0.00 0.00 0.00 0.00 0.00
0.0: 0.03 0.00 0.01 0.00 0.00 0.00 0.00
0.8: 0.02 0.00 0.00 0.00 0.00 0.00 0.00
1.0: 0.05 0.00 0.01 0.00 0.00 0.00 0.00
1.2: 0.13 0.01 0.01 0.00 0.00 0.00 0.00
1.4: 0.16 0.01 0.01 0.01 0.00 0.00 0.01
1.6: 0.13 0.00 0.01 0.00 0.00 0.00 0.01
1.8: 0.10 0.00 0.01 0.00 0.00 0.00 0.00
2.0: 0.15 0.00 0.01 0.00 0.00 0.00 0.01
2.2: 0.15 0.00 0.01 0.00 0.00 0.01 0.01
2.4: 0.20 0.01 0.01 0.01 0.00 0.01 0.01
2.6: 0.28 0.01 0.02 0.01 0.01 0.01 0.01
2.8: 0.30 0.01 0.01 0.01 0.01 0.02 0.01
3.0: 0.32 0.01 0.01 0.01 0.01 0.02 0.01
3.2: 0.33 0.01 0.01 0.01 0.01 0.02 0.01
3.4: 0.34 0.01 0.01 0.01 0.01 0.02 0.01
3.6: 0.41 0.01 0.02 0.01 0.01 0.03 0.01
3.8: 0.43 0.02 0.02 0.01 0.02 0.03 0.01
4.0: 0.44 0.02 0.02 0.01 0.02 0.03 0.01
4.2: 0.39 0.02 0.02 0.01 0.02 0.03 0.01
4.4: 0.40 0.02 0.02 0.01 0.02 0.04 0.01
4.6: 0.43 0.02 0.02 0.01 0.02 0.04 0.01
4.8: 0.44 0.02 0.02 0.01 0.02 0.05 0.01
5.0: 0.43 0.02 0.02 0.01 0.03 0.05 0.01
5.2: 0.47 0.02 0.02 0.01 0.03 0.05 0.01
5.4: 0.47 0.02 0.02 0.01 0.03 0.05 0.01
5.6: 0.42 0.02 0.02 0.01 0.03 0.05 0.01
5.8: 0.41 0.02 0.02 0.01 0.03 0.05 0.01
6.0: 0.48 0.02 0.02 0.01 0.04 0.06 0.01
6.2: 0.45 0.02 0.02 0.01 0.04 0.05 0.01
6.4: 0.46 0.02 0.02 0.01 0.05 0.05 0.01
6.6: 0.49 0.02 0.02 0.01 0.05 0.06 0.01
6.8: 0.46 0.02 0.02 0.01 0.05 0.05 0.01
7.0: 0.49 0.02 0.02 0.01 0.06 0.05 0.01
7.2: 0.41 0.02 0.02 0.01 0.05 0.04 0.01
7.4: 0.39 0.02 0.02 0.01 0.06 0.04 0.01
7.6: 0.30 0.01 0.02 0.01 0.04 0.03 0.00
7.8: 0.21 0.01 0.01 0.00 0.03 0.02 0.00
8.0: 0.18 0.01 0.01 0.00 0.02 0.01 0.00
8.2: 0.18 0.01 0.01 0.00 0.02 0.01 0.00

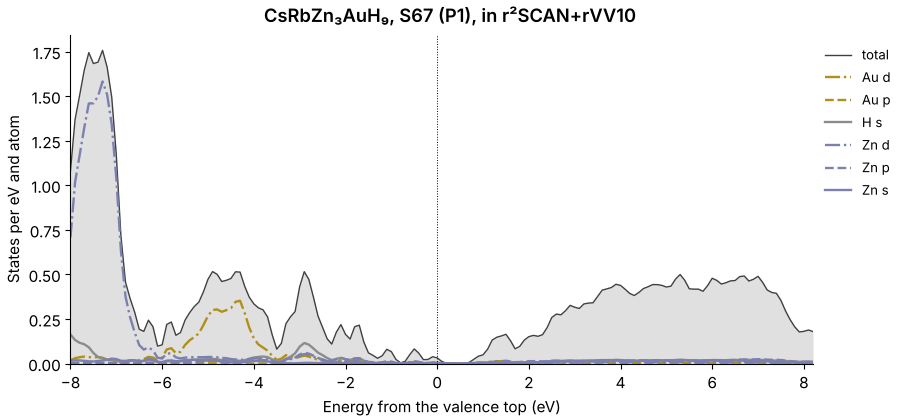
Density of states of S67, smeared by 0.1 eV. The gap on the k-mesh is 0.82 eV. The valence top has most weight on Zn p, and the conduction bottom on Au d. No bands along a path were calculated for this cell of 60 atoms.

S7, an ordered state, has 60 atoms in the cell that was calculated.
Its relaxation, from the learned potential's structure, with the volume in Å³/atom, the pressure in GPa, the largest force in eV/Å and the energy in meV/atom above the last step's:
15.884 -0.35 0.190 +1.43
16.203 -0.78 0.190 +1.70
15.888 -0.05 0.125 +0.28
15.926 -0.09 0.120 +0.24
15.908 -0.08 0.202 +0.29
15.852 -0.02 0.213 +0.14
15.856 -0.01 0.102 +0.08
15.882 +0.01 0.077 +0.04
15.906 +0.29 0.125 +0.04
16.177 -0.49 1.529 +2.07
16.052 -0.35 0.199 +0.36
15.990 -0.17 0.058 +0.10
16.008 -0.18 0.221 +0.11
15.964 +0.41 0.119 +0.06
15.906 -0.13 0.123 +0.04
15.590 +0.37 0.126 +0.41
15.860 -0.02 0.438 +0.12
15.843 -1.10 0.164 +0.07
15.665 -0.07 2.010 +2.70
15.745 +0.14 0.596 +0.57
15.784 +0.07 0.126 +0.19
15.790 +0.06 0.131 +0.13
15.817 +0.04 0.153 +0.10
15.837 +0.04 0.133 +0.07
15.839 +0.01 0.061 +0.04
15.845 +0.09 0.026 +0.02
15.865 -0.01 0.074 +0.01
15.869 +0.02 0.052 0.00
15.874 +0.05 0.012 0.00
15.888 -0.04 0.021 0.00
Relaxed:
P1; a 8.079, b 10.541, c 11.996, α 75.7, β 82.7, γ 74.8
Cs 0.491 0.351 0.374
Cs 0.102 0.236 0.021
Cs 0.561 0.511 0.968
Cs 0.043 0.069 0.434
Rb 0.297 0.795 0.203
Rb 0.801 0.289 0.697
Rb 0.979 0.834 0.834
Rb 0.631 0.738 0.586
Zn 0.019 0.558 0.704
Zn 0.983 0.448 0.423
Zn 0.782 0.617 0.159
Zn 0.084 0.517 0.211
Zn 0.330 0.468 0.731
Zn 0.621 0.133 0.974
Zn 0.505 0.078 0.181
Zn 0.511 0.954 0.917
Zn 0.274 0.107 0.672
Zn 0.587 0.016 0.701
Zn 0.799 0.968 0.249
Zn 0.086 0.623 0.486
H 0.093 0.944 0.995
H 0.800 0.328 0.196
H 0.371 0.781 0.814
H 0.790 0.258 0.198
H 0.004 0.955 0.024
H 0.353 0.728 0.789
H 0.851 0.526 0.777
H 0.397 0.342 0.865
H 0.164 0.580 0.789
H 0.111 0.369 0.313
H 0.955 0.500 0.113
H 0.355 0.883 0.962
H 0.501 0.223 0.080
H 0.495 0.526 0.687
H 0.779 0.204 0.934
H 0.744 0.745 0.023
H 0.260 0.550 0.153
H 0.615 0.559 0.192
H 0.433 0.897 0.388
H 0.244 0.848 0.620
H 0.605 0.605 0.404
H 0.222 0.794 0.598
H 0.386 0.845 0.421
H 0.513 0.617 0.429
H 0.317 0.060 0.225
H 0.840 0.840 0.383
H 0.622 0.086 0.291
H 0.624 0.870 0.803
H 0.441 0.994 0.616
H 0.832 0.368 0.457
H 0.981 0.705 0.602
H 0.964 0.029 0.215
H 0.244 0.691 0.441
H 0.212 0.233 0.537
H 0.756 0.046 0.628
H 0.108 0.050 0.716
Au 0.416 0.209 0.798
Au 0.702 0.877 0.095
Au 0.887 0.708 0.311
Au 0.187 0.367 0.602
Cs has 10 to 12 H at 2.94–3.46 Å; Rb has 6 to 12 H at 2.69–3.30 Å (uncounted ones from 3.23); Zn has 2 or 3 H at 1.59–1.86 Å; Au has 1 H at 1.74–1.75 Å; H–H contacts of 0.75–0.76 Å.
By those neighbours, the Cs polyhedra share corners, edges and faces with one another and form chains; the Rb polyhedra share edges and faces with one another and form sheets; the Zn polyhedra share corners with one another and form isolated groups; no two Au share an anion. All the bonds between cations and anions together form a three-dimensional network.

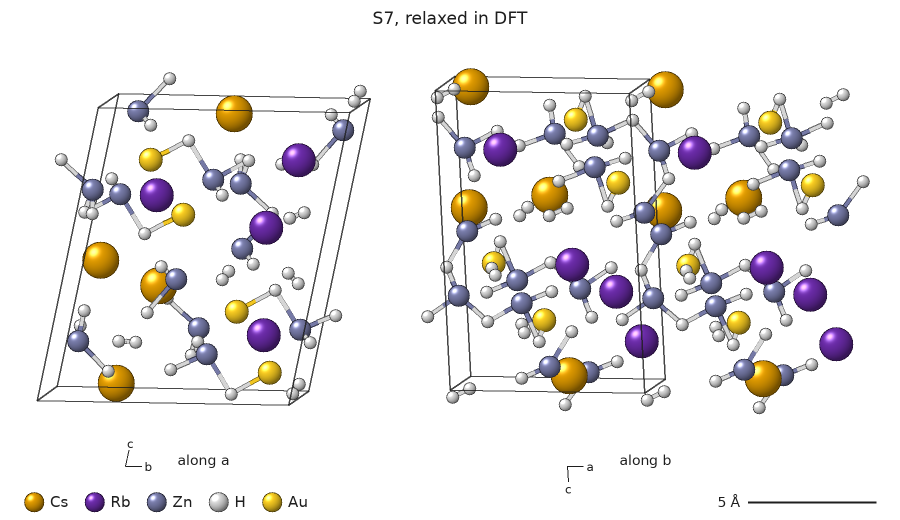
S7, relaxed in DFT, seen along a (left) and along b (right), with its conventional cell outlined. The bonds of Cs and Rb are left out.

Volume 15.89 Å³/atom. Energy +0.8 meV/atom above DFT's lowest, where the learned potential had +0.6 above its own lowest of these.
On the final k-mesh, 3×3×2, the largest force is 0.026 eV/Å.
The gap is 0.90 eV, and direct.
The valence top lies at k = (0.000, 0.000, 0.000) in the calculated cell's axes, and is, by the weights at the k-mesh's own edge, 38% Zn p, 33% Au p, 10% Zn s, 6% Zn d and 4% H s. Its inverse masses along x, y and z are 1.83, 3.58 and 5.66 per electron mass.
The conduction bottom lies at k = (0.000, 0.000, 0.000) in the calculated cell's axes, and is, by the weights at the k-mesh's own edge, 31% Au d, 25% Zn p, 20% Zn s, 6% Au p and 4% H s. Its inverse masses along x, y and z are 1.88, 3.32 and 7.03 per electron mass.
The relaxation and the bands in r²SCAN+rVV10 took 12188 s on 60 CPU cores (Intel(R) Xeon(R) Processor), not counting earlier runs of it.
In our DFT code, on that code's own k-mesh, r²SCAN without rVV10 gives a gap of 0.83 eV and the hybrid with 15.0% exact exchange 1.39 eV. That share is 1/ε∞, with ε∞ = 6.67 from r²SCAN's linear response for a separately relaxed structure of the compound. Adding the shift gives 1.46 eV.
The density of states per eV and atom, smeared by 0.1 eV, against the energy in eV from the valence top. An orbital's share counts only what lies in the atoms' spheres. Energies with no states are left out. Columns: total, H s, Zn p, Zn d, Rb d, Cs d, Au d.
-8.0: 1.07 0.13 0.01 0.74 0.00 0.00 0.02
-7.8: 1.40 0.12 0.01 1.06 0.00 0.00 0.04
-7.6: 1.79 0.09 0.01 1.50 0.00 0.00 0.04
-7.4: 1.81 0.07 0.00 1.57 0.00 0.00 0.04
-7.2: 1.66 0.03 0.00 1.48 0.00 0.00 0.02
-7.0: 1.18 0.02 0.00 1.05 0.00 0.00 0.01
-6.8: 0.44 0.02 0.00 0.33 0.00 0.00 0.01
-6.6: 0.25 0.02 0.00 0.14 0.00 0.00 0.02
-6.4: 0.19 0.02 0.00 0.08 0.00 0.00 0.03
-6.2: 0.19 0.02 0.00 0.06 0.00 0.00 0.03
-6.0: 0.15 0.01 0.00 0.04 0.00 0.00 0.06
-5.8: 0.20 0.01 0.01 0.05 0.00 0.00 0.08
-5.6: 0.17 0.01 0.01 0.03 0.00 0.00 0.07
-5.4: 0.25 0.02 0.01 0.03 0.00 0.00 0.12
-5.2: 0.39 0.03 0.01 0.04 0.00 0.00 0.20
-5.0: 0.46 0.03 0.01 0.04 0.00 0.00 0.26
-4.8: 0.42 0.02 0.01 0.03 0.00 0.00 0.26
-4.6: 0.48 0.02 0.01 0.03 0.00 0.00 0.32
-4.4: 0.53 0.02 0.01 0.03 0.00 0.00 0.34
-4.2: 0.47 0.02 0.01 0.02 0.00 0.00 0.31
-4.0: 0.35 0.04 0.02 0.03 0.00 0.00 0.14
-3.8: 0.31 0.04 0.02 0.03 0.00 0.00 0.09
-3.6: 0.13 0.02 0.01 0.01 0.00 0.00 0.03
-3.4: 0.11 0.02 0.01 0.01 0.00 0.00 0.02
-3.2: 0.34 0.06 0.04 0.03 0.00 0.00 0.05
-3.0: 0.42 0.09 0.05 0.04 0.00 0.00 0.04
-2.8: 0.42 0.10 0.05 0.04 0.00 0.00 0.03
-2.6: 0.32 0.08 0.04 0.03 0.00 0.00 0.02
-2.4: 0.10 0.02 0.01 0.01 0.00 0.00 0.01
-2.2: 0.22 0.03 0.03 0.01 0.00 0.00 0.03
-2.0: 0.11 0.02 0.02 0.01 0.00 0.00 0.01
-1.8: 0.22 0.03 0.03 0.01 0.00 0.00 0.02
-1.6: 0.09 0.01 0.01 0.01 0.00 0.00 0.01
-1.4: 0.05 0.01 0.01 0.00 0.00 0.00 0.00
-1.2: 0.04 0.00 0.01 0.00 0.00 0.00 0.00
-1.0: 0.03 0.00 0.01 0.00 0.00 0.00 0.00
-0.8: 0.04 0.00 0.01 0.00 0.00 0.00 0.00
-0.6: 0.04 0.00 0.01 0.00 0.00 0.00 0.00
-0.4: 0.03 0.00 0.00 0.00 0.00 0.00 0.00
-0.2: 0.05 0.00 0.01 0.00 0.00 0.00 0.00
0.0: 0.03 0.00 0.01 0.00 0.00 0.00 0.00
0.8: 0.02 0.00 0.00 0.00 0.00 0.00 0.00
1.0: 0.10 0.00 0.01 0.00 0.00 0.00 0.01
1.2: 0.16 0.01 0.01 0.01 0.00 0.00 0.01
1.4: 0.12 0.00 0.01 0.00 0.00 0.00 0.01
1.6: 0.09 0.00 0.01 0.00 0.00 0.00 0.00
1.8: 0.11 0.00 0.01 0.00 0.00 0.00 0.00
2.0: 0.16 0.00 0.02 0.00 0.00 0.00 0.01
2.2: 0.17 0.01 0.02 0.00 0.00 0.01 0.01
2.4: 0.18 0.01 0.01 0.01 0.00 0.01 0.00
2.6: 0.23 0.01 0.01 0.01 0.01 0.01 0.01
2.8: 0.30 0.01 0.01 0.01 0.01 0.02 0.01
3.0: 0.36 0.01 0.02 0.01 0.01 0.02 0.01
3.2: 0.37 0.01 0.02 0.01 0.01 0.03 0.01
3.4: 0.36 0.01 0.02 0.01 0.01 0.03 0.01
3.6: 0.41 0.01 0.02 0.01 0.01 0.03 0.01
3.8: 0.40 0.01 0.02 0.01 0.01 0.03 0.01
4.0: 0.40 0.01 0.02 0.01 0.01 0.04 0.01
4.2: 0.35 0.01 0.01 0.01 0.01 0.03 0.01
4.4: 0.39 0.02 0.02 0.01 0.02 0.04 0.01
4.6: 0.44 0.02 0.02 0.01 0.02 0.05 0.01
4.8: 0.46 0.02 0.02 0.01 0.02 0.05 0.01
5.0: 0.48 0.02 0.02 0.01 0.02 0.05 0.01
5.2: 0.45 0.02 0.02 0.01 0.03 0.05 0.01
5.4: 0.42 0.02 0.02 0.01 0.03 0.05 0.01
5.6: 0.42 0.02 0.02 0.01 0.03 0.05 0.01
5.8: 0.43 0.02 0.02 0.01 0.03 0.05 0.01
6.0: 0.42 0.02 0.02 0.01 0.03 0.05 0.01
6.2: 0.47 0.02 0.02 0.01 0.04 0.05 0.01
6.4: 0.44 0.02 0.02 0.01 0.04 0.05 0.01
6.6: 0.46 0.02 0.02 0.01 0.05 0.05 0.01
6.8: 0.49 0.02 0.03 0.01 0.06 0.06 0.01
7.0: 0.50 0.02 0.03 0.01 0.06 0.05 0.01
7.2: 0.46 0.02 0.02 0.01 0.06 0.05 0.01
7.4: 0.49 0.02 0.03 0.01 0.07 0.05 0.01
7.6: 0.45 0.02 0.03 0.01 0.06 0.04 0.01

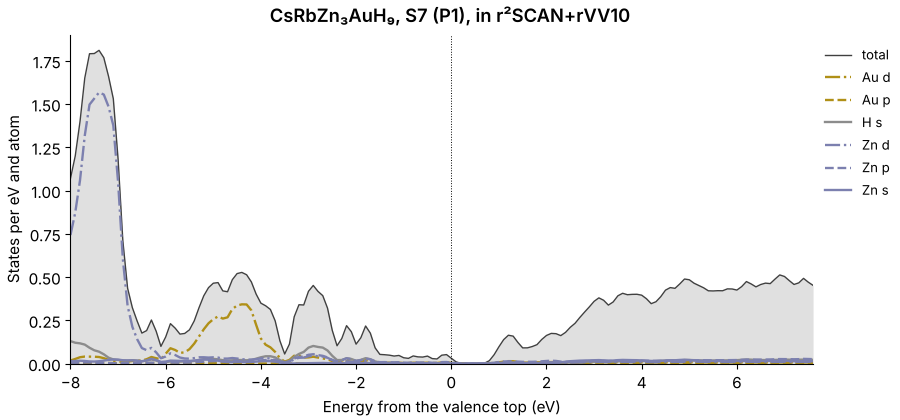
Density of states of S7, smeared by 0.1 eV. The gap on the k-mesh is 0.90 eV. The valence top has most weight on Zn p, and the conduction bottom on Au d. No bands along a path were calculated for this cell of 60 atoms.

S8, an ordered state of polymorph S7, has 60 atoms in the cell that was calculated.
Its relaxation, from the learned potential's structure, with the volume in Å³/atom, the pressure in GPa, the largest force in eV/Å and the energy in meV/atom above the last step's:
15.795 -0.47 0.187 +1.34
15.481 -0.07 0.193 +1.84
15.743 -0.80 0.102 +0.31
15.397 +0.52 0.125 +1.09
15.547 +0.33 0.152 +0.40
15.705 -0.04 0.595 +0.47
15.832 -0.93 0.426 +0.74
15.747 -0.12 0.320 +0.40
15.844 -0.25 0.218 +0.47
15.784 -0.68 0.668 +0.54
15.655 +0.11 1.687 +1.82
15.644 +0.38 0.392 +0.60
15.704 +0.03 0.537 +0.49
15.754 +0.06 0.560 +0.54
15.787 -0.06 0.504 +0.44
15.766 -0.01 0.270 +0.22
15.775 +0.05 0.112 +0.08
15.794 -0.11 0.115 +0.02
15.790 +0.01 0.061 +0.01
15.815 -0.08 0.024 0.00
Relaxed:
P1; a 8.070, b 10.676, c 11.752, α 75.0, β 83.6, γ 76.3
Cs 0.494 0.339 0.380
Cs 0.107 0.262 0.024
Cs 0.010 0.808 0.872
Cs 0.047 0.058 0.441
Rb 0.290 0.797 0.197
Rb 0.577 0.479 0.977
Rb 0.803 0.289 0.694
Rb 0.635 0.743 0.590
Zn 0.025 0.552 0.707
Zn 0.984 0.448 0.414
Zn 0.757 0.622 0.156
Zn 0.067 0.532 0.195
Zn 0.337 0.466 0.728
Zn 0.620 0.132 0.976
Zn 0.503 0.076 0.187
Zn 0.505 0.958 0.911
Zn 0.265 0.110 0.671
Zn 0.580 0.028 0.691
Zn 0.798 0.966 0.250
Zn 0.086 0.621 0.483
H 0.104 0.991 0.987
H 0.800 0.325 0.201
H 0.420 0.745 0.830
H 0.791 0.257 0.199
H 0.017 0.006 0.017
H 0.401 0.693 0.804
H 0.861 0.518 0.787
H 0.407 0.339 0.864
H 0.177 0.570 0.792
H 0.109 0.382 0.295
H 0.924 0.517 0.098
H 0.346 0.888 0.947
H 0.502 0.221 0.085
H 0.502 0.525 0.682
H 0.777 0.207 0.941
H 0.697 0.756 0.022
H 0.229 0.574 0.118
H 0.596 0.555 0.191
H 0.429 0.888 0.393
H 0.257 0.839 0.633
H 0.607 0.597 0.411
H 0.232 0.783 0.616
H 0.384 0.833 0.423
H 0.516 0.607 0.438
H 0.315 0.059 0.230
H 0.846 0.832 0.384
H 0.626 0.076 0.299
H 0.629 0.884 0.794
H 0.426 0.001 0.611
H 0.837 0.364 0.446
H 0.986 0.698 0.603
H 0.962 0.030 0.214
H 0.244 0.690 0.439
H 0.200 0.239 0.533
H 0.731 0.075 0.605
H 0.099 0.052 0.715
Au 0.415 0.211 0.796
Au 0.686 0.879 0.098
Au 0.881 0.707 0.306
Au 0.184 0.368 0.600
Cs has 9 to 11 H at 2.92–3.44 Å; Rb has 6 to 14 H at 2.71–3.36 Å (uncounted ones from 3.43); Zn has 2 or 3 H at 1.58–1.88 Å; Au has 1 H at 1.74–1.75 Å; H–H contacts of 0.75–0.76 Å.
By those neighbours, the Cs polyhedra share corners, edges and faces with one another and form sheets; the Rb polyhedra share edges and faces with one another and form chains; the Zn polyhedra share corners with one another and form isolated groups; no two Au share an anion. All the bonds between cations and anions together form a three-dimensional network.

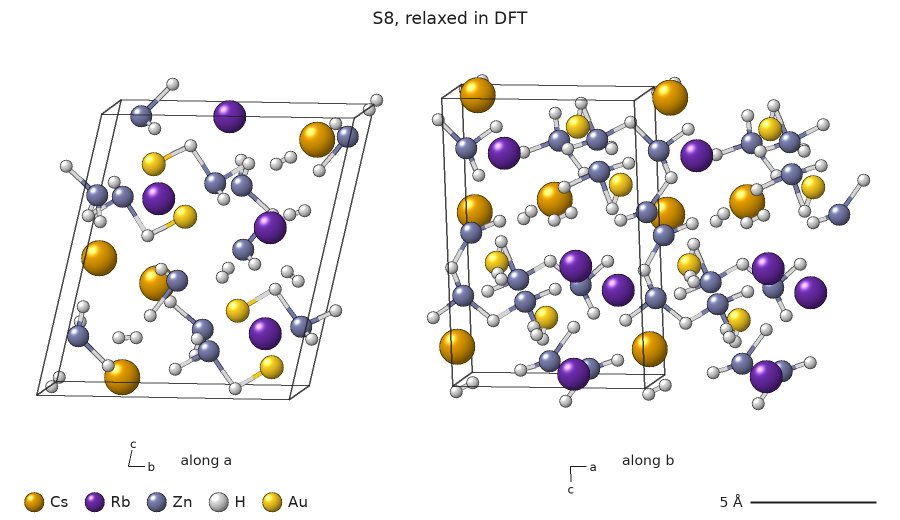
S8, relaxed in DFT, seen along a (left) and along b (right), with its conventional cell outlined. The bonds of Cs and Rb are left out.

Volume 15.81 Å³/atom. Energy +1.2 meV/atom above DFT's lowest, where the learned potential had +0.7 above its own lowest of these.
On the final k-mesh, 3×3×2, the largest force is 0.026 eV/Å.
The gap is 0.92 eV, and direct.
The valence top lies at k = (0.000, 0.000, 0.000) in the calculated cell's axes, and is, by the weights at the k-mesh's own edge, 38% Zn p, 33% Au p, 10% Zn s, 6% Zn d and 4% H s. Its inverse masses along x, y and z are 1.96, 3.41 and 5.53 per electron mass.
The conduction bottom lies at k = (0.000, 0.000, 0.000) in the calculated cell's axes, and is, by the weights at the k-mesh's own edge, 32% Au d, 23% Zn p, 20% Zn s, 6% Au p and 4% H s. Its inverse masses along x, y and z are 2.14, 3.35 and 6.67 per electron mass.
The relaxation and the bands in r²SCAN+rVV10 took 12836 s on 60 CPU cores (Intel(R) Xeon(R) Processor).
In our DFT code, on that code's own k-mesh, r²SCAN without rVV10 gives a gap of 0.78 eV and the hybrid with 15.0% exact exchange 1.36 eV. That share is 1/ε∞, with ε∞ = 6.67 from r²SCAN's linear response for a separately relaxed structure of the compound. Adding the shift gives 1.49 eV.
The density of states per eV and atom, smeared by 0.1 eV, against the energy in eV from the valence top. An orbital's share counts only what lies in the atoms' spheres. Energies with no states are left out. Columns: total, H s, Zn p, Zn d, Rb d, Cs d, Au d.
-8.0: 1.17 0.13 0.00 0.84 0.00 0.00 0.02
-7.8: 1.40 0.14 0.01 1.02 0.00 0.00 0.04
-7.6: 1.83 0.10 0.01 1.51 0.00 0.00 0.04
-7.4: 1.92 0.06 0.00 1.68 0.00 0.00 0.04
-7.2: 1.53 0.03 0.00 1.37 0.00 0.00 0.02
-7.0: 1.08 0.02 0.00 0.95 0.00 0.00 0.01
-6.8: 0.44 0.02 0.00 0.34 0.00 0.00 0.01
-6.6: 0.22 0.02 0.00 0.12 0.00 0.00 0.02
-6.4: 0.21 0.02 0.00 0.08 0.00 0.00 0.03
-6.2: 0.15 0.01 0.00 0.05 0.00 0.00 0.03
-6.0: 0.18 0.01 0.00 0.05 0.00 0.00 0.07
-5.8: 0.20 0.01 0.01 0.05 0.00 0.00 0.08
-5.6: 0.18 0.01 0.01 0.03 0.00 0.00 0.07
-5.4: 0.27 0.02 0.01 0.03 0.00 0.00 0.13
-5.2: 0.41 0.03 0.01 0.03 0.00 0.00 0.22
-5.0: 0.51 0.03 0.01 0.04 0.00 0.00 0.29
-4.8: 0.36 0.02 0.01 0.03 0.00 0.00 0.23
-4.6: 0.47 0.02 0.01 0.03 0.00 0.00 0.30
-4.4: 0.57 0.02 0.01 0.03 0.00 0.00 0.37
-4.2: 0.44 0.02 0.01 0.02 0.00 0.00 0.27
-4.0: 0.36 0.04 0.02 0.03 0.00 0.00 0.14
-3.8: 0.31 0.04 0.02 0.03 0.00 0.00 0.09
-3.6: 0.07 0.01 0.01 0.01 0.00 0.00 0.02
-3.4: 0.13 0.02 0.01 0.01 0.00 0.00 0.02
-3.2: 0.35 0.06 0.04 0.03 0.00 0.00 0.05
-3.0: 0.44 0.10 0.05 0.04 0.00 0.00 0.04
-2.8: 0.40 0.09 0.05 0.04 0.00 0.00 0.03
-2.6: 0.28 0.07 0.03 0.03 0.00 0.00 0.02
-2.4: 0.12 0.02 0.01 0.01 0.00 0.00 0.01
-2.2: 0.23 0.03 0.03 0.01 0.00 0.00 0.03
-2.0: 0.09 0.01 0.01 0.01 0.00 0.00 0.01
-1.8: 0.22 0.03 0.03 0.01 0.00 0.00 0.02
-1.6: 0.08 0.01 0.01 0.01 0.00 0.00 0.01
-1.4: 0.05 0.01 0.01 0.00 0.00 0.00 0.00
-1.2: 0.04 0.00 0.01 0.00 0.00 0.00 0.00
-1.0: 0.03 0.00 0.01 0.00 0.00 0.00 0.00
-0.8: 0.04 0.00 0.01 0.00 0.00 0.00 0.00
-0.6: 0.03 0.00 0.01 0.00 0.00 0.00 0.00
-0.4: 0.03 0.00 0.01 0.00 0.00 0.00 0.00
-0.2: 0.04 0.00 0.01 0.00 0.00 0.00 0.00
0.0: 0.04 0.00 0.01 0.00 0.00 0.00 0.00
0.8: 0.02 0.00 0.00 0.00 0.00 0.00 0.00
1.0: 0.13 0.00 0.01 0.00 0.00 0.00 0.01
1.2: 0.17 0.01 0.02 0.01 0.00 0.00 0.01
1.4: 0.09 0.00 0.01 0.00 0.00 0.00 0.00
1.6: 0.11 0.00 0.01 0.00 0.00 0.00 0.01
1.8: 0.13 0.00 0.01 0.00 0.00 0.00 0.01
2.0: 0.14 0.00 0.01 0.00 0.00 0.00 0.01
2.2: 0.15 0.00 0.01 0.00 0.00 0.00 0.01
2.4: 0.16 0.00 0.01 0.00 0.00 0.01 0.00
2.6: 0.24 0.01 0.01 0.01 0.01 0.01 0.01
2.8: 0.33 0.01 0.02 0.01 0.01 0.02 0.01
3.0: 0.33 0.01 0.02 0.01 0.01 0.02 0.01
3.2: 0.38 0.01 0.02 0.01 0.01 0.02 0.01
3.4: 0.37 0.01 0.02 0.01 0.01 0.03 0.01
3.6: 0.40 0.01 0.02 0.01 0.02 0.03 0.01
3.8: 0.40 0.01 0.02 0.01 0.02 0.03 0.01
4.0: 0.38 0.01 0.02 0.01 0.02 0.03 0.01
4.2: 0.39 0.02 0.02 0.01 0.02 0.04 0.01
4.4: 0.41 0.02 0.02 0.01 0.02 0.04 0.01
4.6: 0.45 0.02 0.02 0.01 0.02 0.05 0.01
4.8: 0.46 0.02 0.02 0.01 0.02 0.05 0.01
5.0: 0.47 0.02 0.02 0.01 0.03 0.05 0.01
5.2: 0.43 0.02 0.02 0.01 0.03 0.05 0.01
5.4: 0.41 0.02 0.02 0.01 0.03 0.04 0.01
5.6: 0.41 0.02 0.02 0.01 0.03 0.04 0.01
5.8: 0.44 0.02 0.02 0.01 0.03 0.05 0.01
6.0: 0.45 0.02 0.02 0.01 0.04 0.05 0.01
6.2: 0.45 0.02 0.02 0.01 0.04 0.05 0.01
6.4: 0.47 0.02 0.02 0.01 0.04 0.06 0.01
6.6: 0.46 0.02 0.02 0.01 0.05 0.06 0.01
6.8: 0.49 0.02 0.03 0.01 0.06 0.06 0.01
7.0: 0.50 0.02 0.03 0.01 0.06 0.06 0.01
7.2: 0.49 0.02 0.03 0.01 0.06 0.05 0.01
7.4: 0.51 0.03 0.03 0.01 0.07 0.05 0.01

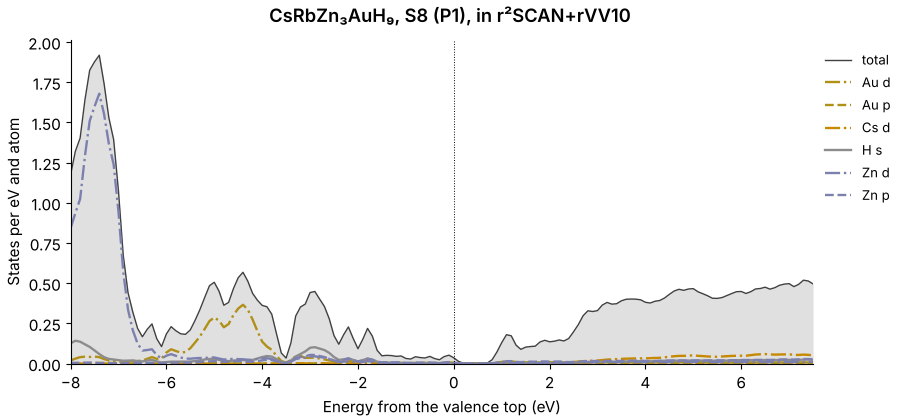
Density of states of S8, smeared by 0.1 eV. The gap on the k-mesh is 0.92 eV. The valence top has most weight on Zn p, and the conduction bottom on Au d. No bands along a path were calculated for this cell of 60 atoms.

S93, an ordered state, has 30 atoms in the cell that was calculated.
Relaxed:
P1; a 7.116, b 7.808, c 9.284, α 86.2, β 75.3, γ 86.4
Cs 0.180 0.434 0.569
Cs 0.604 0.983 0.504
Rb 0.887 0.459 0.067
Rb 0.904 0.944 0.009
Zn 0.341 0.680 0.832
Zn 0.585 0.433 0.788
Zn 0.335 0.222 0.922
Zn 0.454 0.718 0.244
Zn 0.452 0.179 0.154
Zn 0.205 0.963 0.288
H 0.753 0.810 0.766
H 0.887 0.306 0.384
H 0.112 0.020 0.617
H 0.815 0.376 0.417
H 0.861 0.801 0.733
H 0.123 0.055 0.688
H 0.506 0.600 0.677
H 0.490 0.258 0.739
H 0.124 0.225 0.886
H 0.290 0.801 0.400
H 0.291 0.143 0.336
H 0.661 0.175 0.191
H 0.416 0.900 0.824
H 0.809 0.420 0.777
H 0.122 0.683 0.816
H 0.367 0.502 0.253
H 0.981 0.965 0.300
H 0.671 0.709 0.266
Au 0.397 0.899 0.015
Au 0.395 0.501 0.061
Cs has 12 H at 2.85–3.39 Å (uncounted ones from 3.44); Rb has 7 or 8 H at 2.76–3.18 Å; Zn has 2 or 3 H at 1.57–1.83 Å; Au has 1 H at 1.74 Å; H–H contacts of 0.75 Å.
By those neighbours, the Cs polyhedra share corners, edges and faces with one another and form sheets; the Rb polyhedra share edges with one another and form chains; the Zn polyhedra share corners with one another and form isolated groups; no two Au share an anion. All the bonds between cations and anions together form a three-dimensional network.
Volume 16.58 Å³/atom. Energy +3.9 meV/atom above DFT's lowest, where the learned potential had +3.1 above its own lowest of these.
On the final k-mesh, 4×3×3, the largest force is 0.016 eV/Å.
The gap is 0.79 eV, and direct.
The valence top lies at V, off the k-mesh, whose own highest filled level is 34% Zn p, 24% Au p, 11% Zn s, 9% H s and 8% Au d. At V the inverse masses along x, y and z are 0.39, 11.15 and 0.51 per electron mass.
The conduction bottom lies at V, off the k-mesh, whose own lowest empty level is 29% Au p, 17% Zn p, 11% H s, 11% Rb s and 10% Zn d. At V the inverse masses along x, y and z are 0.08, 11.99 and 0.78 per electron mass.
The relaxation and the bands in r²SCAN+rVV10 took 74.32 CPU core-hours.
In our DFT code, on that code's own k-mesh, r²SCAN without rVV10 gives a gap of 0.82 eV and the hybrid with 15.0% exact exchange 1.43 eV. That share is 1/ε∞, with ε∞ = 6.67 from r²SCAN's linear response for a separately relaxed structure of the compound. Adding the shift gives 1.40 eV.
